# The electronic structure of Cs3K4Hg9Au2Cl27, state by state

The nominal charges in Cs3K4Hg9Au2Cl27 are Cs +1, K +1, Hg +2, Au +1 and Cl -1. A search with a learned interatomic potential found its low states, of which a few were chosen to stand for the rest. The states were relaxed in DFT (VASP 6.6.1, r²SCAN+rVV10, PAW, a cutoff of 600 eV, no spin-orbit coupling and no U), keeping their symmetry. They were picked by the potential's energies, as the lowest states of the close polymorphs and of some unlike ones, with samples of the orderings, so some low states are left out. The relaxations used a coarser k-mesh than the final energies and bands. A structure is given by its space group, its conventional cell in Å and degrees, and one atom of each site, with its Wyckoff position and fractional coordinates. Wave vectors and meshes refer to the primitive cell that was calculated, which isn't always the one printed. An atom's neighbours are those within 1.2 times the distance of its nearest, with each distance scaled by the two atoms' covalent radii, and any within the sum of those radii.

F1-1, one ordering of polymorph F1, has 45 atoms in the cell that was calculated.
Its relaxation, from the learned potential's structure, with the volume in Å³/atom, the pressure in GPa, the largest force in eV/Å and the energy in meV/atom above the last step's:
28.851 +0.69 0.276 +2.21
29.432 +0.36 0.274 +2.81
28.771 +0.12 0.057 +0.07
28.816 +0.05 0.030 0.00
Relaxed:
P1; a 9.210, b 9.327, c 15.559, α 101.5, β 97.2, γ 92.1
Cs 0.130 0.401 0.781
Cs 0.596 0.719 0.344
Cs 0.442 0.281 0.484
K 0.711 0.122 0.194
K 0.784 0.490 0.050
K 0.017 0.995 0.929
K 0.269 0.828 0.635
Hg 0.645 0.421 0.783
Hg 0.228 0.994 0.203
Hg 0.409 0.745 0.025
Hg 0.312 0.389 0.099
Hg 0.877 0.062 0.563
Hg 0.095 0.718 0.337
Hg 0.952 0.433 0.477
Hg 0.487 0.120 0.912
Hg 0.775 0.700 0.644
Au 0.653 0.929 0.781
Au 0.073 0.206 0.335
Cl 0.921 0.739 0.496
Cl 0.357 0.065 0.058
Cl 0.220 0.388 0.306
Cl 0.734 0.364 0.378
Cl 0.990 0.963 0.125
Cl 0.814 0.116 0.769
Cl 0.459 0.046 0.292
Cl 0.833 0.569 0.874
Cl 0.289 0.848 0.434
Cl 0.448 0.275 0.701
Cl 0.896 0.587 0.246
Cl 0.809 0.387 0.623
Cl 0.539 0.646 0.563
Cl 0.628 0.997 0.534
Cl 0.079 0.338 0.015
Cl 0.127 0.120 0.595
Cl 0.550 0.411 0.178
Cl 0.000 0.767 0.736
Cl 0.272 0.690 0.181
Cl 0.496 0.745 0.800
Cl 0.463 0.426 0.942
Cl 0.178 0.710 0.941
Cl 0.261 0.061 0.818
Cl 0.923 0.019 0.359
Cl 0.726 0.144 0.996
Cl 0.181 0.491 0.566
Cl 0.644 0.786 0.103
Cs has 9 or 11 Cl at 3.36–3.99 Å; K has 7 or 8 Cl at 3.03–3.61 Å; Hg has 2 or 4 Cl at 2.30–2.83 Å (uncounted ones from 2.84); Au has 2 Cl at 2.29–2.30 Å.
By those neighbours, the Cs polyhedra share corners, edges and faces with one another and form sheets; the K polyhedra share corners and edges with one another and form sheets; no two Hg share an anion; no two Au share an anion. All the bonds between cations and anions together form a three-dimensional network.

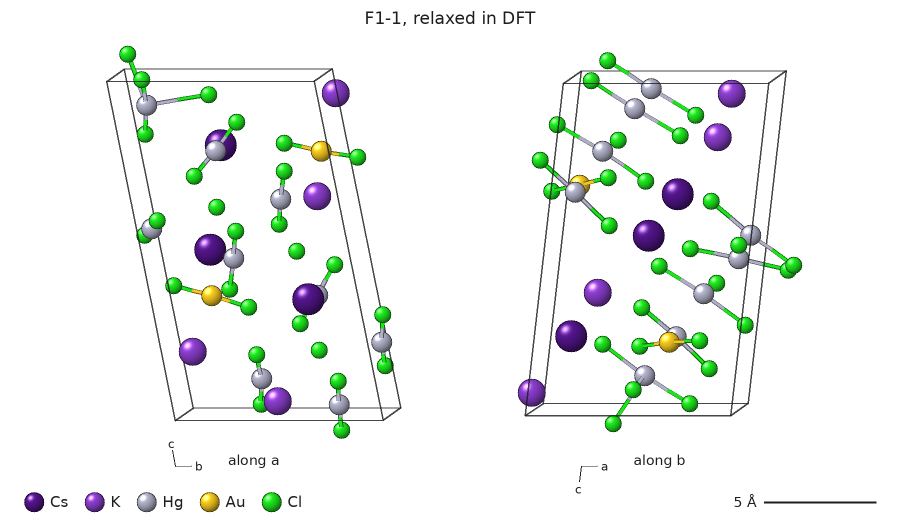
F1-1, relaxed in DFT, seen along a (left) and along b (right), with its conventional cell outlined. The bonds of Cs and K are left out.

Volume 28.82 Å³/atom. Energy 0.0 meV/atom above DFT's lowest, where the learned potential had 0.0 above its own lowest of these.
On the final k-mesh, 3×3×2, the largest force is 0.047 eV/Å.
The gap is 2.72 eV, and the smallest direct one 2.75 eV.
The valence top lies at k = (0.333, 0.333, 0.500) in the calculated cell's axes, and is 47% Cl p, 23% Au d, 23% Hg d and 4% Au s. Its inverse masses along x, y and z are 0.14, -0.16 and 0.47 per electron mass.
The conduction bottom lies at k = (0.000, 0.000, 0.000) in the calculated cell's axes, and is 36% Hg s, 27% Cl p, 14% Hg d, 12% Cl s and 6% Au d. Its inverse masses along x, y and z are 2.53, 1.38 and 1.42 per electron mass.
The relaxation and the bands in r²SCAN+rVV10 took 48.47 CPU core-hours.
In our DFT code, on that code's own k-mesh, r²SCAN without rVV10 gives a gap of 2.73 eV and the hybrid with 30.6% exact exchange 4.91 eV. That share is 1/ε∞, with ε∞ = 3.27 from r²SCAN's linear response for this state. Adding the shift gives 4.90 eV.
The bands nearest the valence top, in eV from it:
Γ: -0.46 -0.34 -0.24 -0.22 -0.14 -0.12 -0.04 -0.03 2.72 3.17 3.43 3.59 3.79 3.84 3.94 4.15
X: -0.38 -0.32 -0.26 -0.24 -0.17 -0.14 -0.09 0.02 3.13 3.18 3.37 3.51 3.57 3.70 3.80 4.22
Y: -0.44 -0.32 -0.24 -0.20 -0.14 -0.12 -0.08 0.01 3.20 3.25 3.53 3.60 3.69 3.73 3.86 4.06
Z: -0.42 -0.33 -0.24 -0.18 -0.15 -0.09 -0.08 -0.03 2.88 2.97 3.45 3.49 3.78 3.90 4.07 4.15
R_2: -0.42 -0.34 -0.29 -0.24 -0.18 -0.13 -0.07 0.02 3.23 3.30 3.57 3.60 3.64 3.79 3.87 3.93
T_2: -0.41 -0.29 -0.24 -0.14 -0.12 -0.10 -0.08 -0.06 3.16 3.27 3.54 3.61 3.70 3.74 3.79 4.26
U_2: -0.43 -0.30 -0.26 -0.23 -0.15 -0.14 -0.04 0.01 3.16 3.17 3.27 3.50 3.69 3.74 3.87 3.96
V_2: -0.42 -0.29 -0.28 -0.25 -0.21 -0.12 -0.05 -0.02 3.23 3.28 3.51 3.63 3.73 3.77 3.85 4.00
0.2 of the way from Γ to X: -0.42 -0.30 -0.25 -0.23 -0.14 -0.12 -0.06 -0.03 2.75 3.17 3.43 3.57 3.80 3.83 3.93 4.11
0.4 of the way from Γ to X: -0.36 -0.31 -0.25 -0.21 -0.15 -0.14 -0.07 -0.03 2.82 3.19 3.41 3.54 3.74 3.83 3.94 4.03
0.6 of the way from Γ to X: -0.41 -0.31 -0.23 -0.20 -0.17 -0.14 -0.07 -0.02 2.92 3.21 3.39 3.54 3.65 3.79 3.90 4.04
0.8 of the way from Γ to X: -0.42 -0.32 -0.24 -0.22 -0.17 -0.14 -0.08 0.01 3.04 3.21 3.37 3.54 3.57 3.74 3.83 4.13
0.2 of the way from Y to Γ: -0.44 -0.32 -0.24 -0.21 -0.14 -0.12 -0.08 0.00 3.17 3.23 3.44 3.64 3.66 3.80 3.85 4.12
0.4 of the way from Y to Γ: -0.44 -0.34 -0.23 -0.20 -0.14 -0.11 -0.07 -0.02 3.07 3.17 3.41 3.62 3.69 3.79 3.95 4.22
0.6 of the way from Y to Γ: -0.44 -0.34 -0.23 -0.21 -0.14 -0.11 -0.06 -0.04 2.90 3.15 3.42 3.62 3.69 3.80 4.04 4.23
0.8 of the way from Y to Γ: -0.46 -0.34 -0.24 -0.22 -0.14 -0.12 -0.04 -0.04 2.77 3.16 3.43 3.60 3.74 3.82 4.02 4.15
0.2 of the way from Γ to Z: -0.46 -0.34 -0.24 -0.22 -0.14 -0.12 -0.04 -0.03 2.73 3.16 3.43 3.57 3.80 3.84 3.95 4.15
0.4 of the way from Γ to Z: -0.46 -0.33 -0.23 -0.20 -0.15 -0.12 -0.04 -0.03 2.76 3.12 3.44 3.54 3.80 3.86 3.98 4.15
0.6 of the way from Γ to Z: -0.44 -0.33 -0.23 -0.19 -0.16 -0.11 -0.05 -0.03 2.80 3.07 3.44 3.51 3.79 3.88 4.02 4.15
0.8 of the way from Γ to Z: -0.43 -0.33 -0.24 -0.18 -0.15 -0.10 -0.07 -0.03 2.85 3.01 3.45 3.49 3.78 3.90 4.05 4.15
0.2 of the way from R_2 to Γ: -0.42 -0.33 -0.28 -0.23 -0.18 -0.14 -0.04 0.00 3.23 3.31 3.52 3.61 3.63 3.71 3.86 4.02
0.4 of the way from R_2 to Γ: -0.39 -0.29 -0.27 -0.20 -0.17 -0.14 -0.04 -0.03 3.20 3.32 3.36 3.57 3.67 3.72 3.88 4.13
0.6 of the way from R_2 to Γ: -0.38 -0.30 -0.23 -0.17 -0.15 -0.14 -0.08 -0.03 3.01 3.22 3.38 3.56 3.67 3.81 3.93 4.16
0.8 of the way from R_2 to Γ: -0.40 -0.33 -0.23 -0.19 -0.14 -0.13 -0.06 -0.03 2.80 3.18 3.42 3.59 3.72 3.81 4.03 4.11
0.2 of the way from Γ to T_2: -0.45 -0.34 -0.23 -0.21 -0.15 -0.12 -0.04 -0.04 2.76 3.18 3.43 3.58 3.74 3.81 4.02 4.16
0.4 of the way from Γ to T_2: -0.44 -0.33 -0.24 -0.18 -0.15 -0.11 -0.07 -0.03 2.86 3.22 3.44 3.57 3.67 3.82 4.07 4.21
0.6 of the way from Γ to T_2: -0.43 -0.31 -0.23 -0.18 -0.14 -0.12 -0.08 -0.02 2.99 3.26 3.46 3.56 3.65 3.80 4.01 4.25
0.8 of the way from Γ to T_2: -0.42 -0.29 -0.23 -0.15 -0.14 -0.12 -0.08 -0.03 3.11 3.28 3.50 3.58 3.68 3.76 3.89 4.25
0.2 of the way from U_2 to Γ: -0.40 -0.29 -0.24 -0.21 -0.17 -0.14 -0.05 0.00 3.06 3.17 3.37 3.51 3.67 3.77 3.85 3.98
0.4 of the way from U_2 to Γ: -0.36 -0.29 -0.22 -0.19 -0.17 -0.14 -0.08 -0.01 2.93 3.16 3.43 3.57 3.65 3.78 3.88 4.03
0.6 of the way from U_2 to Γ: -0.36 -0.29 -0.23 -0.20 -0.15 -0.14 -0.09 -0.02 2.82 3.16 3.44 3.60 3.71 3.78 3.93 4.08
0.8 of the way from U_2 to Γ: -0.41 -0.32 -0.24 -0.22 -0.14 -0.13 -0.06 -0.03 2.75 3.17 3.43 3.59 3.78 3.80 3.94 4.12
0.2 of the way from Γ to V_2: -0.43 -0.31 -0.24 -0.23 -0.15 -0.12 -0.05 -0.04 2.77 3.17 3.44 3.59 3.76 3.79 3.97 4.14
0.4 of the way from Γ to V_2: -0.43 -0.33 -0.25 -0.18 -0.15 -0.12 -0.08 -0.04 2.89 3.19 3.48 3.59 3.67 3.77 3.99 4.11
0.6 of the way from Γ to V_2: -0.45 -0.30 -0.24 -0.19 -0.16 -0.12 -0.11 -0.02 3.05 3.22 3.51 3.58 3.64 3.78 3.96 4.05
0.8 of the way from Γ to V_2: -0.40 -0.30 -0.27 -0.23 -0.20 -0.12 -0.07 -0.01 3.19 3.26 3.50 3.63 3.66 3.77 3.91 4.00
The density of states per eV and atom, smeared by 0.1 eV, against the energy in eV from the valence top. An orbital's share counts only what lies in the atoms' spheres. Energies with no states are left out. Columns: total, Cl p, K d, Cs p, Cs d, Au d, Hg s, Hg p, Hg d.
-6.8: 0.19 0.02 0.00 0.02 0.00 0.00 0.00 0.00 0.09
-6.6: 0.62 0.06 0.00 0.07 0.00 0.00 0.01 0.00 0.31
-6.4: 1.01 0.09 0.00 0.13 0.00 0.00 0.01 0.00 0.52
-6.2: 1.22 0.04 0.00 0.67 0.00 0.00 0.00 0.00 0.26
-6.0: 1.01 0.02 0.00 0.56 0.00 0.00 0.00 0.00 0.24
-5.8: 1.75 0.04 0.00 0.12 0.00 0.00 0.00 0.00 1.32
-5.6: 2.58 0.05 0.00 0.09 0.00 0.01 0.00 0.00 2.05
-5.4: 1.99 0.03 0.00 0.01 0.00 0.01 0.01 0.00 1.65
-5.2: 1.41 0.01 0.00 0.00 0.00 0.01 0.00 0.00 1.21
-5.0: 0.21 0.00 0.00 0.00 0.00 0.00 0.00 0.00 0.18
-4.8: 0.26 0.05 0.00 0.00 0.00 0.07 0.00 0.00 0.03
-4.6: 0.17 0.03 0.00 0.00 0.00 0.05 0.00 0.00 0.02
-4.4: 0.01 0.00 0.00 0.00 0.00 0.00 0.00 0.00 0.00
-4.2: 0.21 0.03 0.00 0.00 0.00 0.01 0.03 0.00 0.03
-4.0: 0.34 0.05 0.00 0.00 0.00 0.01 0.05 0.00 0.05
-3.8: 0.44 0.07 0.00 0.00 0.00 0.01 0.07 0.00 0.07
-3.6: 0.39 0.06 0.00 0.00 0.00 0.02 0.05 0.00 0.06
-3.4: 0.43 0.07 0.00 0.00 0.00 0.06 0.05 0.00 0.05
-3.2: 0.53 0.10 0.00 0.00 0.00 0.13 0.02 0.01 0.03
-3.0: 0.69 0.17 0.00 0.00 0.00 0.12 0.02 0.03 0.02
-2.8: 0.76 0.22 0.00 0.00 0.00 0.08 0.02 0.04 0.02
-2.6: 0.76 0.25 0.00 0.00 0.00 0.03 0.01 0.05 0.01
-2.4: 0.96 0.32 0.00 0.01 0.00 0.03 0.01 0.05 0.02
-2.2: 0.90 0.29 0.00 0.01 0.00 0.03 0.01 0.02 0.03
-2.0: 1.04 0.33 0.00 0.01 0.00 0.06 0.01 0.02 0.03
-1.8: 1.25 0.35 0.00 0.01 0.00 0.21 0.01 0.01 0.04
-1.6: 1.50 0.42 0.00 0.01 0.00 0.29 0.00 0.01 0.06
-1.4: 1.45 0.49 0.00 0.01 0.00 0.13 0.00 0.01 0.06
-1.2: 1.49 0.54 0.00 0.01 0.00 0.06 0.00 0.01 0.07
-1.0: 1.79 0.69 0.00 0.01 0.00 0.04 0.00 0.01 0.08
-0.8: 1.73 0.67 0.00 0.01 0.00 0.04 0.00 0.01 0.07
-0.6: 1.17 0.45 0.00 0.00 0.00 0.04 0.01 0.01 0.06
-0.4: 0.56 0.19 0.00 0.00 0.00 0.06 0.01 0.00 0.04
-0.2: 0.88 0.26 0.00 0.00 0.00 0.20 0.01 0.00 0.05
0.0: 0.47 0.14 0.00 0.00 0.00 0.09 0.01 0.00 0.04
0.2: 0.02 0.01 0.00 0.00 0.00 0.00 0.00 0.00 0.00
2.6: 0.01 0.00 0.00 0.00 0.00 0.00 0.00 0.00 0.00
2.8: 0.02 0.00 0.00 0.00 0.00 0.00 0.00 0.00 0.00
3.0: 0.13 0.02 0.00 0.00 0.00 0.00 0.03 0.00 0.01
3.2: 0.23 0.05 0.00 0.00 0.00 0.00 0.05 0.00 0.02
3.4: 0.30 0.06 0.00 0.00 0.00 0.00 0.06 0.00 0.02
3.6: 0.37 0.07 0.00 0.00 0.00 0.01 0.08 0.00 0.02
3.8: 0.36 0.07 0.00 0.00 0.00 0.01 0.09 0.00 0.02
4.0: 0.27 0.06 0.00 0.00 0.00 0.00 0.07 0.00 0.01
4.2: 0.21 0.05 0.00 0.00 0.00 0.00 0.05 0.00 0.01
4.4: 0.10 0.02 0.00 0.00 0.00 0.00 0.03 0.00 0.01
4.6: 0.07 0.01 0.00 0.00 0.00 0.01 0.01 0.00 0.00
4.8: 0.14 0.02 0.00 0.00 0.00 0.01 0.01 0.01 0.00
5.0: 0.19 0.03 0.00 0.00 0.00 0.01 0.01 0.01 0.00
5.2: 0.10 0.01 0.00 0.00 0.00 0.00 0.01 0.01 0.00
5.4: 0.06 0.00 0.00 0.00 0.00 0.00 0.00 0.01 0.00
5.6: 0.15 0.01 0.00 0.00 0.00 0.00 0.00 0.03 0.00
5.8: 0.33 0.02 0.00 0.00 0.00 0.00 0.01 0.05 0.00
6.0: 0.40 0.02 0.00 0.00 0.00 0.00 0.01 0.05 0.00
6.2: 0.30 0.02 0.00 0.00 0.00 0.00 0.01 0.06 0.00
6.4: 0.28 0.02 0.00 0.00 0.00 0.00 0.01 0.07 0.00
6.6: 0.26 0.02 0.00 0.00 0.00 0.00 0.00 0.06 0.00
6.8: 0.20 0.01 0.00 0.00 0.00 0.00 0.00 0.05 0.00
7.0: 0.30 0.02 0.00 0.00 0.01 0.00 0.01 0.06 0.00
7.2: 0.39 0.02 0.01 0.00 0.01 0.00 0.01 0.06 0.00
7.4: 0.53 0.03 0.01 0.00 0.03 0.00 0.01 0.07 0.00
7.6: 0.60 0.03 0.01 0.00 0.03 0.00 0.00 0.08 0.00
7.8: 0.65 0.03 0.02 0.00 0.04 0.00 0.00 0.07 0.00
8.0: 0.73 0.03 0.03 0.00 0.06 0.00 0.01 0.07 0.00
8.2: 0.83 0.04 0.03 0.00 0.08 0.00 0.01 0.07 0.00
8.4: 0.82 0.04 0.03 0.00 0.08 0.00 0.00 0.06 0.00
8.6: 0.76 0.03 0.04 0.00 0.08 0.00 0.00 0.05 0.00
8.8: 0.83 0.03 0.05 0.00 0.10 0.00 0.00 0.05 0.00
9.0: 0.81 0.03 0.07 0.00 0.09 0.00 0.00 0.05 0.00
9.2: 0.85 0.03 0.09 0.00 0.08 0.00 0.00 0.05 0.00
9.4: 0.87 0.04 0.11 0.00 0.08 0.00 0.00 0.05 0.01
9.6: 0.85 0.04 0.14 0.00 0.06 0.00 0.00 0.04 0.00
9.8: 0.86 0.04 0.15 0.00 0.05 0.00 0.00 0.04 0.01
10.0: 0.84 0.04 0.16 0.00 0.04 0.00 0.00 0.05 0.01
10.2: 0.86 0.04 0.16 0.01 0.04 0.00 0.00 0.05 0.01
10.4: 0.80 0.04 0.14 0.01 0.03 0.00 0.00 0.04 0.01
10.6: 0.79 0.03 0.11 0.01 0.03 0.00 0.00 0.04 0.01
10.8: 0.79 0.03 0.10 0.01 0.02 0.00 0.00 0.04 0.01
11.0: 0.80 0.03 0.10 0.01 0.02 0.00 0.00 0.04 0.01

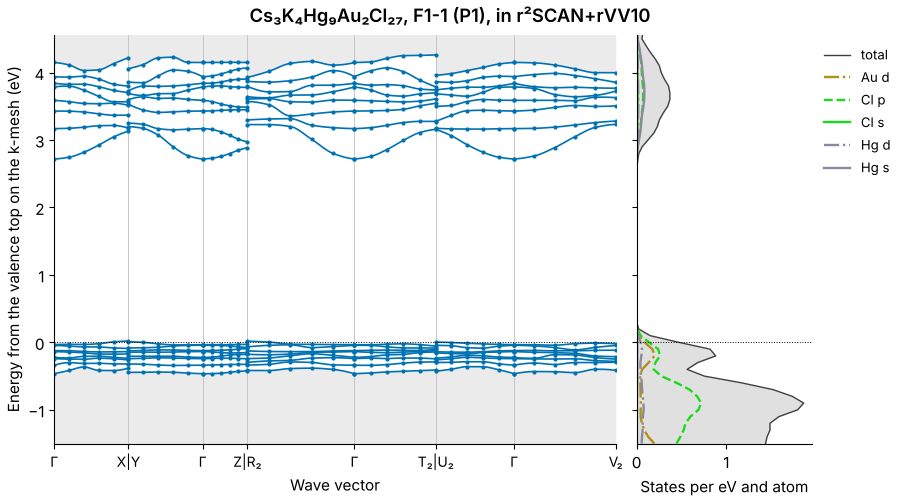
Bands and density of states of F1-1, in its cell of 45 atoms. The gap is 2.72 eV and indirect. The valence top lies at k = (0.33, 0.33, 0.50) in the calculated cell's axes with most weight on Cl p, and the conduction bottom at Γ with most on Hg s. Dots are calculated levels and lines join them in order of energy; only 16 bands round the valence top were kept, and any others lie in the grey areas.

F1-12, an ordering of polymorph F1, has 45 atoms in the cell that was calculated.
Relaxed:
P1; a 9.228, b 9.342, c 15.674, α 102.0, β 96.0, γ 92.8
Cs 0.003 0.966 0.929
Cs 0.597 0.721 0.342
Cs 0.439 0.280 0.486
K 0.722 0.124 0.199
K 0.792 0.493 0.051
K 0.272 0.832 0.632
K 0.111 0.409 0.761
Hg 0.636 0.436 0.787
Hg 0.237 0.988 0.207
Hg 0.415 0.730 0.019
Hg 0.318 0.379 0.103
Hg 0.871 0.065 0.567
Hg 0.094 0.721 0.336
Hg 0.948 0.435 0.475
Hg 0.487 0.118 0.913
Hg 0.771 0.697 0.638
Au 0.650 0.931 0.778
Au 0.076 0.212 0.340
Cl 0.919 0.742 0.493
Cl 0.352 0.048 0.057
Cl 0.225 0.391 0.308
Cl 0.730 0.370 0.379
Cl 0.993 0.946 0.143
Cl 0.799 0.127 0.765
Cl 0.466 0.052 0.293
Cl 0.850 0.548 0.870
Cl 0.287 0.854 0.431
Cl 0.425 0.321 0.703
Cl 0.900 0.586 0.245
Cl 0.808 0.387 0.623
Cl 0.536 0.647 0.560
Cl 0.623 0.998 0.533
Cl 0.084 0.336 0.026
Cl 0.120 0.124 0.606
Cl 0.554 0.405 0.179
Cl 0.999 0.757 0.725
Cl 0.283 0.688 0.179
Cl 0.503 0.742 0.800
Cl 0.479 0.422 0.946
Cl 0.195 0.669 0.928
Cl 0.271 0.069 0.814
Cl 0.925 0.030 0.369
Cl 0.718 0.147 0.002
Cl 0.175 0.492 0.564
Cl 0.647 0.789 0.100
Cs has 9 or 11 Cl at 3.36–4.04 Å (uncounted ones from 4.04); K has 7 or 8 Cl at 3.03–3.78 Å (uncounted ones from 3.82); Hg has 2 or 3 Cl at 2.31–2.81 Å (uncounted ones from 2.82); Au has 2 Cl at 2.28–2.30 Å.
By those neighbours, the Cs polyhedra share edges with one another and form isolated groups and chains; the K polyhedra share corners and edges with one another and form chains; no two Hg share an anion; no two Au share an anion. All the bonds between cations and anions together form a three-dimensional network.
Volume 29.14 Å³/atom. Energy +5.6 meV/atom above DFT's lowest, where the learned potential had +4.9 above its own lowest of these.
On the final k-mesh, 3×3×2, the largest force is 0.035 eV/Å.
The gap is 2.71 eV, and the smallest direct one 2.74 eV.
The valence top lies at k = (0.000, 0.333, 0.500) in the calculated cell's axes, and is 61% Cl p, 25% Hg d, 7% Au d and 4% Hg s. Its inverse masses along x, y and z are 0.46, 0.30 and 0.20 per electron mass.
The conduction bottom lies at k = (0.000, 0.000, 0.000) in the calculated cell's axes, and is 36% Hg s, 27% Cl p, 14% Hg d, 12% Cl s and 6% Au d. Its inverse masses along x, y and z are 2.65, 1.38 and 1.47 per electron mass.
The relaxation and the bands in r²SCAN+rVV10 took 2480 s on 60 CPU cores (Intel(R) Xeon(R) Processor).
In our DFT code, on that code's own k-mesh, r²SCAN without rVV10 gives a gap of 2.71 eV and the hybrid with 30.6% exact exchange 4.90 eV. That share is 1/ε∞, with ε∞ = 3.27 from r²SCAN's linear response for F1-1, since this one's own ε∞ wasn't calculated. Adding the shift gives 4.90 eV.

F1-2, an ordering of polymorph F1, has 45 atoms in the cell that was calculated.
Its relaxation, from the learned potential's structure, with the volume in Å³/atom, the pressure in GPa, the largest force in eV/Å and the energy in meV/atom above the last step's:
28.868 +0.69 0.273 +2.18
29.449 +0.36 0.269 +2.77
28.756 +0.14 0.070 +0.05
28.844 +0.04 0.024 0.00
Relaxed:
P1; a 9.213, b 9.313, c 15.596, α 101.4, β 97.3, γ 92.3
Cs 0.286 0.844 0.635
Cs 0.135 0.408 0.777
Cs 0.599 0.722 0.341
K 0.712 0.127 0.197
K 0.785 0.496 0.051
K 0.018 0.996 0.933
K 0.456 0.294 0.485
Hg 0.641 0.407 0.776
Hg 0.233 0.001 0.210
Hg 0.410 0.749 0.025
Hg 0.313 0.392 0.096
Hg 0.855 0.063 0.556
Hg 0.094 0.697 0.329
Hg 0.950 0.429 0.475
Hg 0.491 0.125 0.918
Hg 0.776 0.696 0.643
Au 0.655 0.924 0.787
Au 0.075 0.203 0.340
Cl 0.919 0.739 0.497
Cl 0.362 0.066 0.063
Cl 0.235 0.384 0.319
Cl 0.722 0.360 0.385
Cl 0.996 0.964 0.128
Cl 0.806 0.112 0.765
Cl 0.461 0.063 0.301
Cl 0.834 0.545 0.871
Cl 0.279 0.850 0.418
Cl 0.439 0.277 0.686
Cl 0.894 0.552 0.247
Cl 0.809 0.387 0.624
Cl 0.546 0.632 0.555
Cl 0.604 0.005 0.526
Cl 0.079 0.340 0.015
Cl 0.103 0.129 0.589
Cl 0.550 0.413 0.177
Cl 0.994 0.766 0.742
Cl 0.272 0.692 0.181
Cl 0.507 0.740 0.814
Cl 0.466 0.430 0.941
Cl 0.178 0.710 0.942
Cl 0.262 0.076 0.828
Cl 0.915 0.017 0.356
Cl 0.732 0.147 0.999
Cl 0.187 0.479 0.555
Cl 0.645 0.790 0.106
Cs has 9 or 11 Cl at 3.35–3.98 Å; K has 7 or 8 Cl at 3.02–3.63 Å; Hg has 2 or 4 Cl at 2.30–2.82 Å (uncounted ones from 2.85); Au has 2 Cl at 2.29–2.30 Å.
By those neighbours, the Cs polyhedra share corners, edges and faces with one another and form sheets; the K polyhedra share corners and edges with one another and form sheets; no two Hg share an anion; no two Au share an anion. All the bonds between cations and anions together form a three-dimensional network.

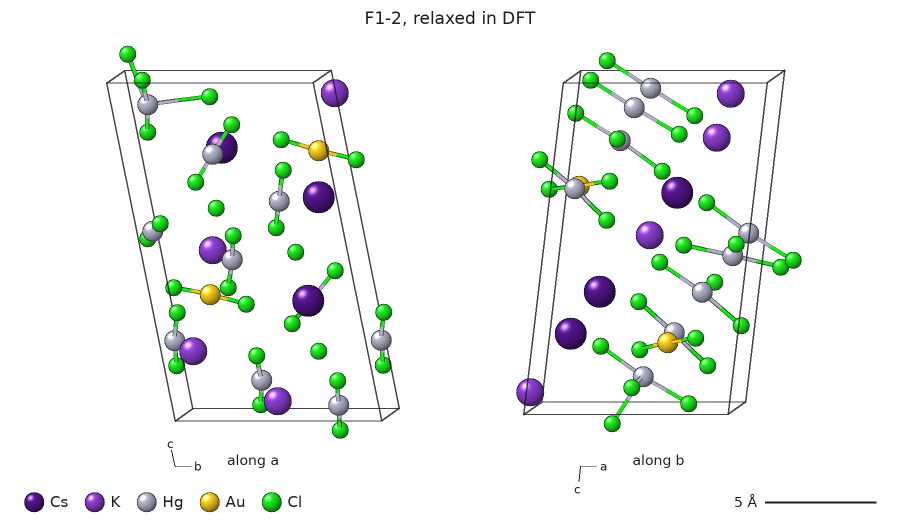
F1-2, relaxed in DFT, seen along a (left) and along b (right), with its conventional cell outlined. The bonds of Cs and K are left out.

Volume 28.84 Å³/atom. Energy +0.1 meV/atom above DFT's lowest, where the learned potential had 0.0 above its own lowest of these.
On the final k-mesh, 3×3×2, the largest force is 0.032 eV/Å.
The gap is 2.72 eV, and the smallest direct one 2.75 eV.
The valence top lies at k = (0.333, 0.333, 0.500) in the calculated cell's axes, and is 46% Cl p, 24% Au d, 22% Hg d and 5% Au s. Its inverse masses along x, y and z are 0.09, -0.08 and 0.37 per electron mass.
The conduction bottom lies at k = (0.000, 0.000, 0.000) in the calculated cell's axes, and is 36% Hg s, 27% Cl p, 14% Hg d, 12% Cl s and 6% Au d. Its inverse masses along x, y and z are 2.56, 1.39 and 1.43 per electron mass.
The relaxation and the bands in r²SCAN+rVV10 took 43.55 CPU core-hours.
In our DFT code, on that code's own k-mesh, r²SCAN without rVV10 gives a gap of 2.73 eV and the hybrid with 30.6% exact exchange 4.92 eV. That share is 1/ε∞, with ε∞ = 3.27 from r²SCAN's linear response for F1-1. Adding the shift gives 4.90 eV.
The density of states per eV and atom, smeared by 0.1 eV, against the energy in eV from the valence top. An orbital's share counts only what lies in the atoms' spheres. Energies with no states are left out. Columns: total, Cl p, Cs p, Au d, Hg s, Hg p, Hg d.
-6.8: 0.19 0.02 0.02 0.00 0.00 0.00 0.09
-6.6: 0.61 0.06 0.06 0.00 0.01 0.00 0.31
-6.4: 1.05 0.09 0.13 0.00 0.01 0.00 0.55
-6.2: 1.18 0.04 0.66 0.00 0.00 0.00 0.24
-6.0: 1.00 0.02 0.56 0.00 0.00 0.00 0.24
-5.8: 1.79 0.04 0.12 0.00 0.00 0.00 1.34
-5.6: 2.63 0.05 0.09 0.01 0.00 0.00 2.09
-5.4: 1.94 0.03 0.01 0.01 0.01 0.00 1.61
-5.2: 1.44 0.01 0.00 0.01 0.00 0.00 1.24
-5.0: 0.18 0.00 0.00 0.00 0.00 0.00 0.15
-4.8: 0.27 0.05 0.00 0.08 0.00 0.00 0.03
-4.6: 0.16 0.03 0.00 0.05 0.00 0.00 0.02
-4.4: 0.01 0.00 0.00 0.00 0.00 0.00 0.00
-4.2: 0.20 0.03 0.00 0.01 0.03 0.00 0.03
-4.0: 0.34 0.05 0.00 0.01 0.05 0.00 0.05
-3.8: 0.45 0.07 0.00 0.01 0.07 0.00 0.07
-3.6: 0.40 0.06 0.00 0.02 0.06 0.00 0.06
-3.4: 0.41 0.07 0.00 0.05 0.04 0.00 0.05
-3.2: 0.54 0.11 0.00 0.13 0.02 0.01 0.03
-3.0: 0.71 0.18 0.00 0.13 0.02 0.03 0.02
-2.8: 0.75 0.21 0.00 0.08 0.02 0.04 0.02
-2.6: 0.75 0.25 0.00 0.03 0.01 0.05 0.01
-2.4: 0.97 0.32 0.01 0.03 0.01 0.05 0.02
-2.2: 0.92 0.30 0.01 0.03 0.01 0.03 0.03
-2.0: 1.04 0.33 0.01 0.06 0.01 0.02 0.03
-1.8: 1.23 0.35 0.01 0.20 0.01 0.01 0.04
-1.6: 1.52 0.42 0.01 0.30 0.00 0.01 0.06
-1.4: 1.42 0.47 0.01 0.13 0.00 0.01 0.06
-1.2: 1.48 0.54 0.01 0.06 0.00 0.01 0.07
-1.0: 1.81 0.70 0.01 0.04 0.00 0.01 0.08
-0.8: 1.72 0.67 0.01 0.04 0.00 0.01 0.07
-0.6: 1.16 0.44 0.00 0.04 0.01 0.01 0.06
-0.4: 0.56 0.19 0.00 0.06 0.01 0.00 0.04
-0.2: 0.89 0.26 0.00 0.20 0.01 0.00 0.05
0.0: 0.47 0.14 0.00 0.09 0.01 0.00 0.04
0.2: 0.02 0.01 0.00 0.00 0.00 0.00 0.00
2.6: 0.01 0.00 0.00 0.00 0.00 0.00 0.00
2.8: 0.03 0.00 0.00 0.00 0.00 0.00 0.00
3.0: 0.13 0.02 0.00 0.00 0.03 0.00 0.01
3.2: 0.23 0.05 0.00 0.00 0.05 0.00 0.02
3.4: 0.30 0.06 0.00 0.00 0.07 0.00 0.02
3.6: 0.38 0.07 0.00 0.01 0.09 0.00 0.02
3.8: 0.35 0.07 0.00 0.01 0.08 0.00 0.02
4.0: 0.27 0.06 0.00 0.00 0.06 0.00 0.01
4.2: 0.20 0.04 0.00 0.00 0.05 0.00 0.01
4.4: 0.10 0.02 0.00 0.00 0.03 0.00 0.01
4.6: 0.07 0.01 0.00 0.01 0.01 0.00 0.00
4.8: 0.14 0.02 0.00 0.01 0.01 0.01 0.00
5.0: 0.19 0.03 0.00 0.01 0.01 0.01 0.00
5.2: 0.09 0.01 0.00 0.00 0.01 0.01 0.00
5.4: 0.06 0.00 0.00 0.00 0.00 0.01 0.00
5.6: 0.14 0.01 0.00 0.00 0.00 0.03 0.00
5.8: 0.32 0.02 0.00 0.00 0.01 0.05 0.00
6.0: 0.42 0.02 0.00 0.00 0.01 0.05 0.00

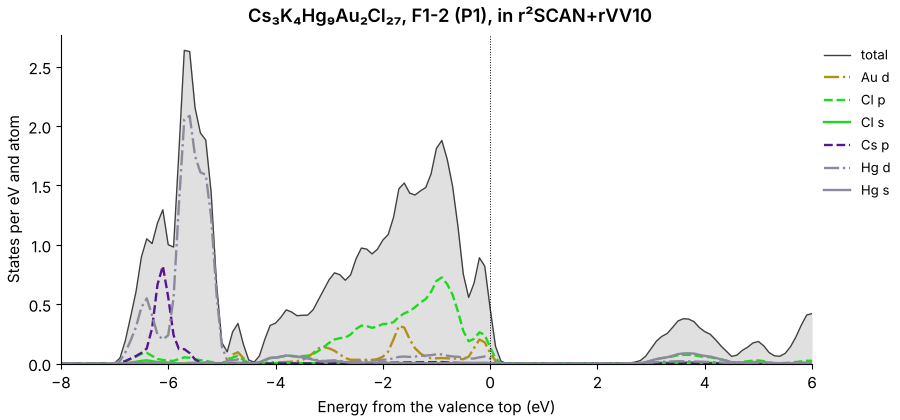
Density of states of F1-2, smeared by 0.1 eV. The gap on the k-mesh is 2.72 eV. The valence top has most weight on Cl p, and the conduction bottom on Hg s. No bands along a path were calculated for this cell of 45 atoms.

F1-4, an ordering of polymorph F1, has 45 atoms in the cell that was calculated.
Its relaxation, from the learned potential's structure, with the volume in Å³/atom, the pressure in GPa, the largest force in eV/Å and the energy in meV/atom above the last step's:
28.988 +0.69 0.275 +2.36
29.571 +0.36 0.267 +2.95
28.888 +0.12 0.063 +0.19
28.973 +0.01 0.043 +0.10
28.935 +0.01 0.118 +0.69
28.918 +0.06 0.080 +0.15
28.876 +0.04 0.060 +0.06
28.697 +0.16 0.078 +0.17
28.826 +0.12 0.033 +0.05
29.075 -0.01 0.072 +0.12
28.952 +0.03 0.026 0.00
Relaxed:
P1; a 9.207, b 9.306, c 15.663, α 101.4, β 96.8, γ 92.8
Cs 0.730 0.143 0.199
Cs 0.129 0.401 0.780
Cs 0.603 0.728 0.344
K 0.786 0.498 0.049
K 0.014 0.987 0.925
K 0.266 0.823 0.632
K 0.461 0.304 0.493
Hg 0.632 0.429 0.781
Hg 0.232 0.998 0.209
Hg 0.403 0.746 0.025
Hg 0.310 0.390 0.093
Hg 0.865 0.064 0.563
Hg 0.100 0.693 0.335
Hg 0.954 0.432 0.482
Hg 0.487 0.118 0.909
Hg 0.779 0.698 0.644
Au 0.644 0.916 0.777
Au 0.091 0.209 0.347
Cl 0.922 0.738 0.499
Cl 0.364 0.068 0.060
Cl 0.243 0.395 0.323
Cl 0.724 0.373 0.394
Cl 0.003 0.950 0.121
Cl 0.804 0.101 0.760
Cl 0.448 0.064 0.308
Cl 0.828 0.567 0.872
Cl 0.288 0.830 0.433
Cl 0.442 0.283 0.690
Cl 0.897 0.562 0.246
Cl 0.811 0.389 0.627
Cl 0.542 0.648 0.563
Cl 0.614 0.016 0.523
Cl 0.075 0.332 0.015
Cl 0.117 0.112 0.600
Cl 0.544 0.433 0.174
Cl 0.004 0.761 0.736
Cl 0.272 0.694 0.185
Cl 0.484 0.734 0.799
Cl 0.460 0.426 0.938
Cl 0.173 0.704 0.944
Cl 0.262 0.059 0.817
Cl 0.942 0.016 0.366
Cl 0.730 0.152 0.984
Cl 0.190 0.479 0.562
Cl 0.642 0.787 0.098
Cs has 8 or 11 Cl at 3.33–4.06 Å (uncounted ones from 4.01); K has 7 or 8 Cl at 3.03–3.60 Å; Hg has 2 or 3 Cl at 2.31–2.83 Å (uncounted ones from 2.83); Au has 2 Cl at 2.29 Å.
By those neighbours, the Cs polyhedra share edges and faces with one another and form isolated groups and chains; the K polyhedra share edges with one another and form isolated groups; no two Hg share an anion; no two Au share an anion. All the bonds between cations and anions together form a three-dimensional network.

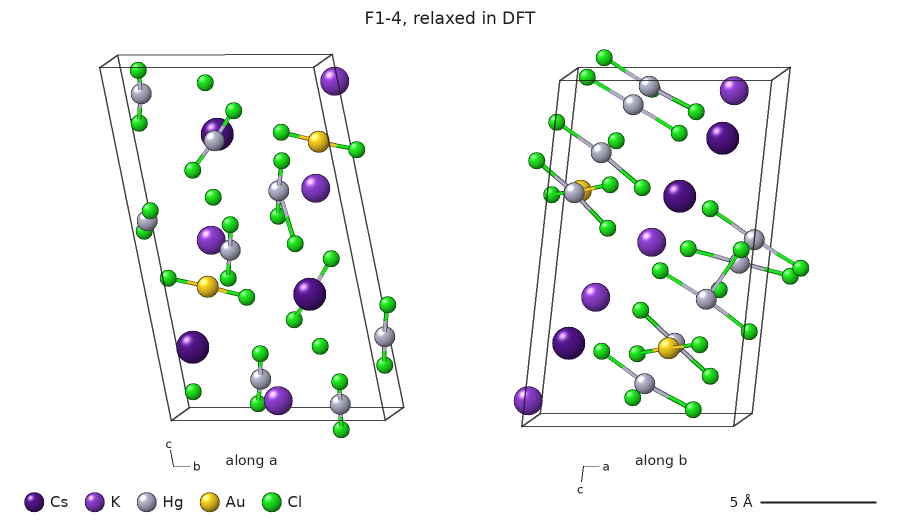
F1-4, relaxed in DFT, seen along a (left) and along b (right), with its conventional cell outlined. The bonds of Cs and K are left out.

Volume 28.95 Å³/atom. Energy +1.7 meV/atom above DFT's lowest, where the learned potential had +1.6 above its own lowest of these.
On the final k-mesh, 3×3×2, the largest force is 0.025 eV/Å.
The gap is 2.71 eV, and the smallest direct one 2.74 eV.
The valence top lies at k = (0.333, 0.333, 0.500) in the calculated cell's axes, and is 46% Cl p, 24% Au d, 22% Hg d and 5% Au s. Its inverse masses along x, y and z are 0.28, 0.07 and 0.45 per electron mass.
The conduction bottom lies at k = (0.000, 0.000, 0.000) in the calculated cell's axes, and is 36% Hg s, 27% Cl p, 14% Hg d, 12% Cl s and 6% Au d. Its inverse masses along x, y and z are 2.65, 1.36 and 1.45 per electron mass.
The relaxation and the bands in r²SCAN+rVV10 took 5003 s on 60 CPU cores (Intel(R) Xeon(R) Processor).
In our DFT code, on that code's own k-mesh, r²SCAN without rVV10 gives a gap of 2.73 eV and the hybrid with 30.6% exact exchange 4.92 eV. That share is 1/ε∞, with ε∞ = 3.27 from r²SCAN's linear response for F1-1, since this one's own ε∞ wasn't calculated. Adding the shift gives 4.90 eV.
The density of states per eV and atom, smeared by 0.1 eV, against the energy in eV from the valence top. An orbital's share counts only what lies in the atoms' spheres. Energies with no states are left out. Columns: total, Cl p, Cs p, Cs d, Au d, Hg s, Hg p, Hg d.
-6.8: 0.20 0.02 0.03 0.00 0.00 0.00 0.00 0.09
-6.6: 0.77 0.07 0.10 0.00 0.00 0.01 0.00 0.38
-6.4: 1.04 0.08 0.19 0.00 0.00 0.01 0.00 0.50
-6.2: 1.39 0.04 0.84 0.00 0.00 0.00 0.00 0.24
-6.0: 0.71 0.02 0.35 0.00 0.00 0.00 0.00 0.22
-5.8: 1.93 0.04 0.08 0.00 0.00 0.00 0.00 1.51
-5.6: 2.63 0.05 0.07 0.00 0.01 0.00 0.00 2.11
-5.4: 1.87 0.03 0.01 0.00 0.01 0.01 0.00 1.55
-5.2: 1.34 0.01 0.00 0.00 0.01 0.00 0.00 1.15
-5.0: 0.13 0.00 0.00 0.00 0.01 0.00 0.00 0.10
-4.8: 0.30 0.06 0.00 0.00 0.09 0.00 0.00 0.04
-4.6: 0.12 0.02 0.00 0.00 0.03 0.00 0.00 0.02
-4.4: 0.01 0.00 0.00 0.00 0.00 0.00 0.00 0.00
-4.2: 0.23 0.03 0.00 0.00 0.01 0.04 0.00 0.03
-4.0: 0.38 0.05 0.00 0.00 0.01 0.06 0.00 0.05
-3.8: 0.44 0.07 0.00 0.00 0.01 0.07 0.00 0.07
-3.6: 0.39 0.06 0.00 0.00 0.02 0.05 0.00 0.06
-3.4: 0.40 0.07 0.00 0.00 0.06 0.04 0.00 0.04
-3.2: 0.56 0.11 0.00 0.00 0.14 0.02 0.01 0.03
-3.0: 0.71 0.18 0.00 0.00 0.12 0.02 0.03 0.03
-2.8: 0.71 0.20 0.00 0.00 0.07 0.02 0.04 0.02
-2.6: 0.78 0.26 0.00 0.00 0.03 0.01 0.05 0.01
-2.4: 0.93 0.31 0.00 0.00 0.03 0.01 0.04 0.02
-2.2: 0.91 0.30 0.01 0.00 0.03 0.01 0.03 0.02
-2.0: 1.08 0.35 0.01 0.00 0.06 0.01 0.02 0.03
-1.8: 1.30 0.36 0.01 0.00 0.24 0.01 0.01 0.05
-1.6: 1.51 0.43 0.01 0.00 0.29 0.00 0.01 0.06
-1.4: 1.47 0.50 0.01 0.00 0.11 0.00 0.01 0.07
-1.2: 1.48 0.55 0.01 0.00 0.05 0.00 0.01 0.07
-1.0: 1.77 0.68 0.01 0.00 0.04 0.00 0.01 0.07
-0.8: 1.76 0.68 0.01 0.00 0.05 0.00 0.01 0.07
-0.6: 1.08 0.41 0.00 0.00 0.04 0.01 0.01 0.06
-0.4: 0.55 0.18 0.00 0.00 0.06 0.01 0.00 0.04
-0.2: 0.87 0.26 0.00 0.00 0.20 0.01 0.00 0.05
0.0: 0.43 0.13 0.00 0.00 0.08 0.01 0.00 0.04
0.2: 0.02 0.01 0.00 0.00 0.00 0.00 0.00 0.00
2.6: 0.01 0.00 0.00 0.00 0.00 0.00 0.00 0.00
2.8: 0.03 0.00 0.00 0.00 0.00 0.01 0.00 0.00
3.0: 0.13 0.02 0.00 0.00 0.00 0.03 0.00 0.01
3.2: 0.23 0.05 0.00 0.00 0.00 0.05 0.00 0.02
3.4: 0.32 0.06 0.00 0.00 0.00 0.07 0.00 0.02
3.6: 0.35 0.07 0.00 0.00 0.01 0.08 0.00 0.02
3.8: 0.36 0.07 0.00 0.00 0.01 0.08 0.00 0.02
4.0: 0.27 0.06 0.00 0.00 0.00 0.06 0.00 0.01
4.2: 0.19 0.04 0.00 0.00 0.00 0.05 0.00 0.01
4.4: 0.11 0.03 0.00 0.00 0.00 0.03 0.00 0.01
4.6: 0.08 0.01 0.00 0.00 0.01 0.01 0.00 0.00
4.8: 0.13 0.02 0.00 0.00 0.01 0.01 0.01 0.00
5.0: 0.20 0.03 0.00 0.00 0.02 0.01 0.01 0.00
5.2: 0.11 0.01 0.00 0.00 0.00 0.01 0.01 0.00
5.4: 0.06 0.00 0.00 0.00 0.00 0.00 0.01 0.00
5.6: 0.17 0.01 0.00 0.00 0.00 0.00 0.04 0.00
5.8: 0.33 0.02 0.00 0.00 0.00 0.01 0.05 0.00
6.0: 0.40 0.02 0.00 0.00 0.00 0.01 0.05 0.00
6.2: 0.28 0.02 0.00 0.00 0.00 0.01 0.06 0.00
6.4: 0.29 0.02 0.00 0.00 0.00 0.01 0.07 0.00
6.6: 0.26 0.02 0.00 0.00 0.00 0.00 0.06 0.00
6.8: 0.27 0.01 0.00 0.01 0.00 0.01 0.06 0.00
7.0: 0.35 0.02 0.00 0.01 0.00 0.01 0.06 0.00
7.2: 0.32 0.02 0.00 0.01 0.00 0.00 0.05 0.00
7.4: 0.51 0.03 0.00 0.03 0.00 0.01 0.07 0.00
7.6: 0.65 0.03 0.00 0.04 0.00 0.00 0.08 0.00
7.8: 0.69 0.03 0.00 0.05 0.00 0.00 0.07 0.00
8.0: 0.74 0.03 0.00 0.07 0.00 0.00 0.07 0.00
8.2: 0.80 0.03 0.00 0.08 0.00 0.01 0.06 0.00
8.4: 0.75 0.03 0.00 0.07 0.00 0.00 0.06 0.00
8.6: 0.68 0.03 0.00 0.07 0.00 0.00 0.05 0.00

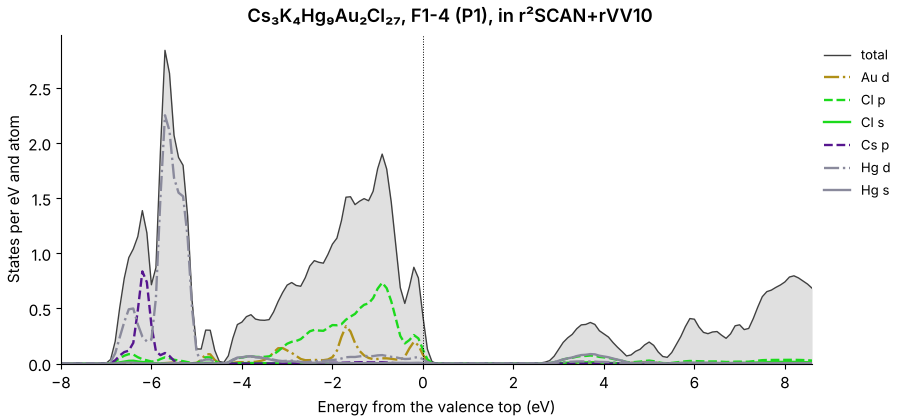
Density of states of F1-4, smeared by 0.1 eV. The gap on the k-mesh is 2.71 eV. The valence top has most weight on Cl p, and the conduction bottom on Hg s. No bands along a path were calculated for this cell of 45 atoms.

F1-SQS, a special quasirandom structure of polymorph F1, has 45 atoms in the cell that was calculated.
Relaxed:
P1; a 9.203, b 9.720, c 15.021, α 95.3, β 97.8, γ 91.1
Cs 0.731 0.898 0.441
Cs 0.877 0.436 0.213
Cs 0.523 0.364 0.519
K 0.286 0.006 0.766
K 0.249 0.476 0.955
K 0.930 0.053 0.026
K 0.349 0.875 0.215
Hg 0.392 0.452 0.232
Hg 0.743 0.011 0.733
Hg 0.645 0.744 0.055
Hg 0.657 0.337 0.883
Hg 0.128 0.125 0.362
Hg 0.874 0.648 0.826
Hg 0.016 0.434 0.530
Hg 0.472 0.124 0.045
Hg 0.205 0.712 0.416
Au 0.486 0.716 0.622
Au 0.918 0.188 0.645
Cl 0.234 0.710 0.591
Cl 0.614 0.039 0.896
Cl 0.794 0.370 0.702
Cl 0.209 0.339 0.617
Cl 0.962 0.957 0.828
Cl 0.161 0.142 0.192
Cl 0.528 0.056 0.636
Cl 0.206 0.575 0.156
Cl 0.736 0.731 0.644
Cl 0.559 0.300 0.293
Cl 0.113 0.625 0.796
Cl 0.185 0.425 0.378
Cl 0.461 0.663 0.396
Cl 0.360 0.029 0.414
Cl 0.904 0.352 0.955
Cl 0.886 0.190 0.385
Cl 0.421 0.333 0.801
Cl 0.022 0.814 0.317
Cl 0.630 0.650 0.853
Cl 0.627 0.694 0.220
Cl 0.552 0.403 0.054
Cl 0.904 0.736 0.045
Cl 0.666 0.043 0.146
Cl 0.038 0.000 0.592
Cl 0.236 0.149 0.964
Cl 0.831 0.549 0.450
Cl 0.389 0.790 0.007
Cs has 8 to 11 Cl at 3.30–4.06 Å; K has 7 or 8 Cl at 3.04–3.69 Å; Hg has 2 to 4 Cl at 2.31–2.85 Å (uncounted ones from 2.88); Au has 2 Cl at 2.29–2.30 Å.
By those neighbours, the Cs polyhedra share corners, edges and faces with one another and form sheets; the K polyhedra share corners and edges with one another and form sheets; the Hg polyhedra share corners with one another and form isolated groups; no two Au share an anion. All the bonds between cations and anions together form a three-dimensional network.
Volume 29.43 Å³/atom. Energy +27.4 meV/atom above DFT's lowest, where the learned potential had +23.6 above its own lowest of these.
On the final k-mesh, 3×3×2, the largest force is 0.041 eV/Å.
The gap is 2.64 eV, and direct to within 0.005 eV.
The valence top lies at k = (0.333, 0.000, 0.000) in the calculated cell's axes, and is 43% Cl p, 38% Au d, 9% Hg d and 8% Au s. Its inverse masses along x, y and z are 0.05, 0.10 and 0.53 per electron mass.
The conduction bottom lies at k = (0.000, 0.000, 0.000) in the calculated cell's axes, and is 38% Hg s, 29% Cl p, 13% Cl s, 10% Hg d and 5% Au d. Its inverse masses along x, y and z are 2.08, 1.36 and 1.44 per electron mass.
The relaxation and the bands in r²SCAN+rVV10 took 74.72 CPU core-hours.
In our DFT code, on that code's own k-mesh, r²SCAN without rVV10 gives a gap of 2.67 eV and the hybrid with 30.6% exact exchange 4.87 eV. That share is 1/ε∞, with ε∞ = 3.27 from r²SCAN's linear response for F1-1. Adding the shift gives 4.85 eV.

S10, an ordered state, has 45 atoms in the cell that was calculated.
Its relaxation, from the learned potential's structure, with the volume in Å³/atom, the pressure in GPa, the largest force in eV/Å and the energy in meV/atom above the last step's:
29.150 +0.68 0.281 +2.78
29.737 +0.37 0.280 +3.52
28.962 +0.17 0.118 +0.59
29.135 -0.09 0.080 +0.66
29.088 +0.03 0.089 +0.67
28.965 +0.27 0.142 +0.84
28.971 +0.14 0.041 +0.26
28.932 +0.12 0.102 +0.12
28.907 +0.09 0.051 +0.13
28.945 +0.07 0.065 +0.04
29.029 +0.03 0.022 0.00
Relaxed:
P1; a 9.208, b 9.422, c 15.519, α 101.1, β 97.0, γ 93.6
Cs 0.131 0.364 0.768
Cs 0.592 0.680 0.334
Cs 0.271 0.803 0.633
K 0.699 0.088 0.179
K 0.920 0.576 0.053
K 0.010 0.956 0.925
K 0.447 0.249 0.476
Hg 0.229 0.956 0.201
Hg 0.402 0.694 0.016
Hg 0.667 0.178 0.722
Hg 0.307 0.336 0.094
Hg 0.868 0.998 0.533
Hg 0.081 0.650 0.327
Hg 0.948 0.384 0.466
Hg 0.482 0.102 0.913
Hg 0.761 0.631 0.654
Au 0.655 0.599 0.834
Au 0.063 0.150 0.329
Cl 0.908 0.695 0.496
Cl 0.358 0.016 0.055
Cl 0.222 0.335 0.310
Cl 0.721 0.314 0.376
Cl 0.988 0.922 0.119
Cl 0.444 0.266 0.684
Cl 0.456 0.018 0.295
Cl 0.801 0.419 0.858
Cl 0.276 0.794 0.415
Cl 0.505 0.778 0.820
Cl 0.883 0.515 0.237
Cl 0.811 0.329 0.611
Cl 0.537 0.588 0.560
Cl 0.610 0.965 0.523
Cl 0.066 0.286 0.023
Cl 0.115 0.087 0.565
Cl 0.539 0.371 0.178
Cl 0.986 0.700 0.744
Cl 0.252 0.652 0.172
Cl 0.858 0.032 0.746
Cl 0.433 0.398 0.944
Cl 0.163 0.668 0.937
Cl 0.253 0.048 0.821
Cl 0.900 0.961 0.340
Cl 0.726 0.121 0.981
Cl 0.185 0.444 0.545
Cl 0.638 0.746 0.098
Cs has 8 to 11 Cl at 3.37–3.90 Å; K has 7 or 8 Cl at 3.09–3.68 Å; Hg has 2 or 4 Cl at 2.30–2.83 Å (uncounted ones from 2.82); Au has 2 Cl at 2.27–2.30 Å.
By those neighbours, the Cs polyhedra share corners and edges with one another and form sheets; the K polyhedra share corners and edges with one another and form sheets; no two Hg share an anion; no two Au share an anion. All the bonds between cations and anions together form a three-dimensional network.

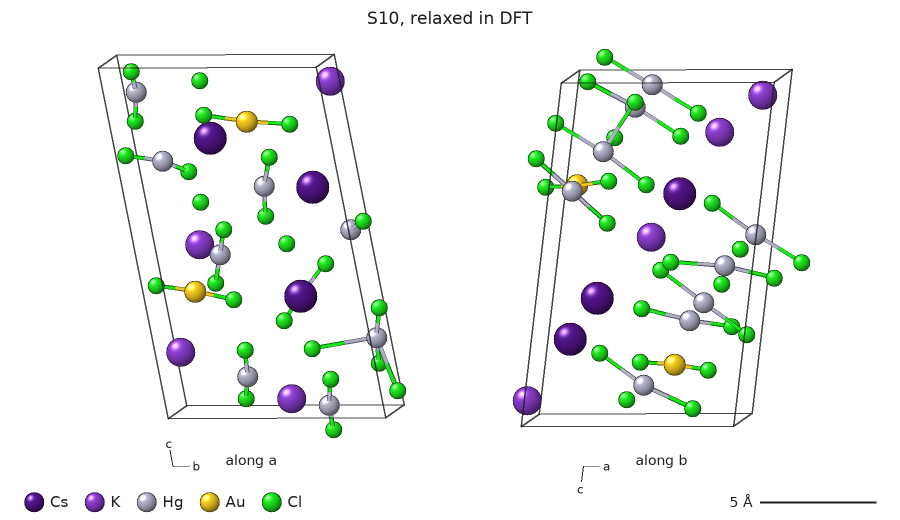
S10, relaxed in DFT, seen along a (left) and along b (right), with its conventional cell outlined. The bonds of Cs and K are left out.

Volume 29.03 Å³/atom. Energy +3.4 meV/atom above DFT's lowest, where the learned potential had +1.5 above its own lowest of these.
On the final k-mesh, 3×3×2, the largest force is 0.023 eV/Å.
The gap is 2.63 eV, and the smallest direct one 2.69 eV.
The valence top lies at k = (-0.333, 0.333, 0.500) in the calculated cell's axes, and is 46% Cl p, 34% Au d, 14% Hg d and 3% Au s. Its inverse masses along x, y and z are 0.18, 0.39 and 0.04 per electron mass.
The conduction bottom lies at k = (0.000, 0.000, 0.000) in the calculated cell's axes, and is 36% Hg s, 28% Cl p, 14% Hg d, 12% Cl s and 6% Au d. Its inverse masses along x, y and z are 2.53, 1.35 and 1.33 per electron mass.
The relaxation and the bands in r²SCAN+rVV10 took 6030 s on 60 CPU cores (Intel(R) Xeon(R) Processor).
In our DFT code, on that code's own k-mesh, r²SCAN without rVV10 gives a gap of 2.66 eV and the hybrid with 30.6% exact exchange 4.90 eV. That share is 1/ε∞, with ε∞ = 3.27 from r²SCAN's linear response for F1-1, since this one's own ε∞ wasn't calculated. Adding the shift gives 4.87 eV.
The density of states per eV and atom, smeared by 0.1 eV, against the energy in eV from the valence top. An orbital's share counts only what lies in the atoms' spheres. Energies with no states are left out. Columns: total, Cl p, Cs p, Cs d, Au d, Hg s, Hg p, Hg d.
-7.0: 0.07 0.01 0.01 0.00 0.00 0.00 0.00 0.04
-6.8: 0.45 0.04 0.06 0.00 0.00 0.00 0.00 0.22
-6.6: 0.76 0.06 0.14 0.00 0.00 0.01 0.00 0.35
-6.4: 1.29 0.07 0.52 0.00 0.00 0.01 0.00 0.41
-6.2: 1.31 0.04 0.67 0.00 0.00 0.00 0.00 0.34
-6.0: 1.11 0.03 0.15 0.00 0.00 0.00 0.00 0.75
-5.8: 2.06 0.04 0.07 0.00 0.00 0.00 0.00 1.62
-5.6: 2.28 0.04 0.03 0.00 0.01 0.00 0.00 1.86
-5.4: 1.72 0.02 0.01 0.00 0.01 0.00 0.00 1.44
-5.2: 0.83 0.01 0.00 0.00 0.00 0.00 0.00 0.70
-5.0: 0.24 0.02 0.00 0.00 0.03 0.00 0.00 0.13
-4.8: 0.29 0.05 0.01 0.00 0.07 0.00 0.00 0.04
-4.6: 0.05 0.01 0.00 0.00 0.01 0.00 0.00 0.01
-4.4: 0.10 0.01 0.00 0.00 0.00 0.01 0.00 0.01
-4.2: 0.34 0.05 0.00 0.00 0.01 0.05 0.00 0.05
-4.0: 0.36 0.06 0.00 0.00 0.01 0.05 0.00 0.05
-3.8: 0.38 0.06 0.00 0.00 0.02 0.05 0.00 0.05
-3.6: 0.45 0.07 0.00 0.00 0.03 0.06 0.00 0.06
-3.4: 0.36 0.06 0.00 0.00 0.05 0.03 0.00 0.04
-3.2: 0.58 0.14 0.00 0.00 0.10 0.02 0.02 0.03
-3.0: 0.86 0.24 0.00 0.00 0.11 0.02 0.04 0.03
-2.8: 0.78 0.24 0.00 0.00 0.07 0.01 0.04 0.02
-2.6: 0.89 0.29 0.00 0.00 0.03 0.01 0.05 0.02
-2.4: 0.88 0.29 0.01 0.00 0.03 0.01 0.03 0.02
-2.2: 0.88 0.29 0.01 0.00 0.04 0.01 0.02 0.03
-2.0: 1.03 0.32 0.01 0.00 0.08 0.01 0.02 0.03
-1.8: 1.34 0.41 0.01 0.00 0.17 0.01 0.01 0.05
-1.6: 1.54 0.51 0.01 0.00 0.14 0.00 0.01 0.07
-1.4: 1.62 0.54 0.01 0.00 0.16 0.00 0.01 0.07
-1.2: 1.78 0.63 0.01 0.00 0.15 0.00 0.01 0.08
-1.0: 1.71 0.65 0.01 0.00 0.07 0.00 0.01 0.07
-0.8: 1.35 0.51 0.01 0.00 0.06 0.01 0.01 0.06
-0.6: 0.83 0.30 0.00 0.00 0.05 0.01 0.01 0.05
-0.4: 0.63 0.19 0.00 0.00 0.12 0.01 0.00 0.04
-0.2: 0.68 0.19 0.00 0.00 0.16 0.01 0.00 0.05
0.0: 0.39 0.11 0.00 0.00 0.10 0.00 0.00 0.02
0.2: 0.02 0.01 0.00 0.00 0.00 0.00 0.00 0.00
2.6: 0.01 0.00 0.00 0.00 0.00 0.00 0.00 0.00
2.8: 0.06 0.01 0.00 0.00 0.00 0.01 0.00 0.00
3.0: 0.18 0.03 0.00 0.00 0.00 0.04 0.00 0.01
3.2: 0.25 0.05 0.00 0.00 0.00 0.05 0.00 0.02
3.4: 0.35 0.07 0.00 0.00 0.01 0.08 0.00 0.02
3.6: 0.38 0.08 0.00 0.00 0.01 0.09 0.00 0.02
3.8: 0.32 0.06 0.00 0.00 0.00 0.08 0.00 0.02
4.0: 0.28 0.06 0.00 0.00 0.00 0.07 0.00 0.01
4.2: 0.14 0.03 0.00 0.00 0.00 0.04 0.00 0.01
4.4: 0.04 0.01 0.00 0.00 0.00 0.01 0.00 0.00
4.6: 0.08 0.01 0.00 0.00 0.01 0.01 0.01 0.00
4.8: 0.14 0.02 0.00 0.00 0.01 0.01 0.01 0.00
5.0: 0.17 0.02 0.00 0.00 0.02 0.01 0.01 0.00
5.2: 0.10 0.01 0.00 0.00 0.01 0.00 0.01 0.00
5.4: 0.12 0.01 0.00 0.00 0.00 0.00 0.03 0.00
5.6: 0.23 0.01 0.00 0.00 0.00 0.01 0.04 0.00
5.8: 0.37 0.02 0.00 0.00 0.00 0.01 0.05 0.00
6.0: 0.26 0.01 0.00 0.00 0.00 0.01 0.04 0.00
6.2: 0.21 0.01 0.00 0.00 0.00 0.00 0.04 0.00
6.4: 0.37 0.02 0.00 0.01 0.00 0.01 0.07 0.00
6.6: 0.37 0.02 0.00 0.01 0.00 0.01 0.08 0.00
6.8: 0.35 0.02 0.00 0.01 0.00 0.01 0.07 0.00
7.0: 0.34 0.02 0.00 0.01 0.00 0.00 0.06 0.00
7.2: 0.49 0.03 0.00 0.02 0.00 0.01 0.07 0.00
7.4: 0.51 0.03 0.00 0.03 0.00 0.00 0.06 0.00
7.6: 0.62 0.03 0.00 0.04 0.00 0.00 0.07 0.00
7.8: 0.72 0.03 0.00 0.05 0.00 0.01 0.07 0.00
8.0: 0.78 0.03 0.00 0.07 0.00 0.01 0.07 0.00
8.2: 0.82 0.03 0.00 0.08 0.00 0.00 0.06 0.00
8.4: 0.73 0.03 0.00 0.07 0.00 0.00 0.05 0.00

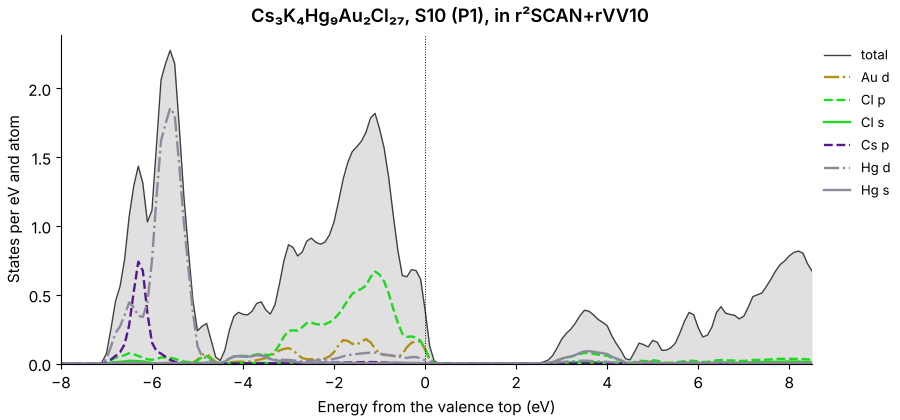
Density of states of S10, smeared by 0.1 eV. The gap on the k-mesh is 2.63 eV. The valence top has most weight on Cl p, and the conduction bottom on Hg s. No bands along a path were calculated for this cell of 45 atoms.

S105, an ordered state, has 45 atoms in the cell that was calculated.
Relaxed:
P1; a 9.082, b 9.408, c 15.733, α 101.6, β 94.4, γ 96.8
Cs 0.753 0.132 0.176
Cs 0.585 0.678 0.338
Cs 0.983 0.938 0.928
K 0.923 0.558 0.062
K 0.114 0.400 0.747
K 0.275 0.804 0.620
K 0.458 0.256 0.483
Hg 0.614 0.389 0.775
Hg 0.270 0.952 0.202
Hg 0.417 0.697 0.995
Hg 0.342 0.352 0.096
Hg 0.832 0.043 0.568
Hg 0.055 0.876 0.385
Hg 0.952 0.419 0.452
Hg 0.490 0.101 0.898
Hg 0.768 0.652 0.638
Au 0.636 0.874 0.769
Au 0.098 0.448 0.289
Cl 0.901 0.723 0.496
Cl 0.377 0.030 0.054
Cl 0.272 0.296 0.304
Cl 0.931 0.602 0.263
Cl 0.016 0.904 0.147
Cl 0.833 0.498 0.859
Cl 0.486 0.017 0.302
Cl 0.796 0.070 0.751
Cl 0.267 0.773 0.416
Cl 0.408 0.269 0.682
Cl 0.874 0.026 0.366
Cl 0.802 0.350 0.611
Cl 0.530 0.599 0.558
Cl 0.576 0.972 0.529
Cl 0.082 0.282 0.063
Cl 0.095 0.084 0.589
Cl 0.594 0.428 0.148
Cl 0.001 0.717 0.724
Cl 0.303 0.658 0.155
Cl 0.477 0.680 0.791
Cl 0.412 0.386 0.921
Cl 0.167 0.648 0.930
Cl 0.270 0.004 0.807
Cl 0.715 0.352 0.374
Cl 0.731 0.185 0.969
Cl 0.179 0.452 0.540
Cl 0.673 0.774 0.038
Cs has 9 or 10 Cl at 3.37–3.87 Å; K has 8 or 9 Cl at 3.10–3.74 Å; Hg has 2 to 4 Cl at 2.31–2.81 Å (uncounted ones from 2.83); Au has 2 Cl at 2.28–2.29 Å.
By those neighbours, the Cs polyhedra share corners, edges and faces with one another and form sheets; the K polyhedra share corners and edges with one another and form sheets; no two Hg share an anion; no two Au share an anion. All the bonds between cations and anions together form a three-dimensional network.
Volume 28.90 Å³/atom. Energy +6.8 meV/atom above DFT's lowest, where the learned potential had +5.9 above its own lowest of these.
On the final k-mesh, 3×3×2, the largest force is 0.017 eV/Å.
The gap is 2.64 eV, and the smallest direct one 2.71 eV.
The valence top lies at k = (0.000, 0.333, 0.000) in the calculated cell's axes, and is 54% Cl p, 21% Au d and 19% Hg d. Its inverse masses along x, y and z are 0.35, 0.24 and 0.12 per electron mass.
The conduction bottom lies at k = (0.000, 0.000, 0.000) in the calculated cell's axes, and is 36% Hg s, 27% Cl p, 13% Hg d, 12% Cl s and 6% Au d. Its inverse masses along x, y and z are 2.85, 1.35 and 1.31 per electron mass.
The relaxation and the bands in r²SCAN+rVV10 took 148.86 CPU core-hours.
In our DFT code, on that code's own k-mesh, r²SCAN without rVV10 gives a gap of 2.64 eV and the hybrid with 30.6% exact exchange 4.88 eV. That share is 1/ε∞, with ε∞ = 3.27 from r²SCAN's linear response for F1-1, since this one's own ε∞ wasn't calculated. Adding the shift gives 4.87 eV.

S12, an ordered state, has 45 atoms in the cell that was calculated.
Relaxed:
P1; a 9.246, b 9.421, c 15.468, α 100.3, β 97.9, γ 94.7
Cs 0.671 0.059 0.213
Cs 0.116 0.362 0.793
Cs 0.954 0.917 0.913
K 0.781 0.488 0.068
K 0.545 0.622 0.370
K 0.273 0.779 0.632
K 0.315 0.146 0.488
Hg 0.573 0.429 0.792
Hg 0.209 0.869 0.169
Hg 0.404 0.701 0.978
Hg 0.298 0.323 0.103
Hg 0.846 0.005 0.523
Hg 0.008 0.765 0.342
Hg 0.927 0.382 0.453
Hg 0.483 0.083 0.906
Hg 0.761 0.649 0.643
Au 0.727 0.123 0.688
Au 0.167 0.287 0.269
Cl 0.874 0.698 0.485
Cl 0.345 0.022 0.053
Cl 0.343 0.135 0.293
Cl 0.986 0.435 0.256
Cl 0.988 0.964 0.140
Cl 0.407 0.253 0.689
Cl 0.679 0.330 0.397
Cl 0.810 0.520 0.870
Cl 0.251 0.793 0.416
Cl 0.403 0.648 0.796
Cl 0.780 0.722 0.249
Cl 0.804 0.323 0.633
Cl 0.521 0.585 0.570
Cl 0.597 0.962 0.451
Cl 0.064 0.291 0.018
Cl 0.081 0.046 0.614
Cl 0.535 0.394 0.184
Cl 0.000 0.692 0.720
Cl 0.401 0.731 0.198
Cl 0.650 0.925 0.742
Cl 0.444 0.391 0.947
Cl 0.150 0.651 0.982
Cl 0.260 0.005 0.813
Cl 0.979 0.076 0.384
Cl 0.717 0.152 0.988
Cl 0.169 0.441 0.524
Cl 0.656 0.779 0.021
Cs has 10 or 11 Cl at 3.41–4.09 Å; K has 7 or 8 Cl at 3.05–3.69 Å; Hg has 2 or 3 Cl at 2.32–2.77 Å (uncounted ones from 2.82); Au has 2 Cl at 2.28–2.30 Å.
By those neighbours, the Cs polyhedra share corners, edges and faces with one another and form sheets; the K polyhedra share corners and edges with one another and form chains; the Hg polyhedra share corners with one another and form isolated groups; no two Au share an anion. All the bonds between cations and anions together form a three-dimensional network.
Volume 29.00 Å³/atom. Energy +4.3 meV/atom above DFT's lowest, where the learned potential had +1.7 above its own lowest of these.
On the final k-mesh, 3×3×2, the largest force is 0.015 eV/Å.
The gap is 2.62 eV, and the smallest direct one 2.69 eV.
The valence top lies at k = (-0.333, 0.333, 0.000) in the calculated cell's axes, and is 39% Cl p, 36% Au d, 15% Hg d and 7% Au s. Its inverse masses along x, y and z are 0.15, 0.16 and 0.03 per electron mass.
The conduction bottom lies at k = (0.000, 0.000, 0.000) in the calculated cell's axes, and is 34% Hg s, 29% Cl p, 14% Hg d, 12% Cl s and 5% Au d. Its inverse masses along x, y and z are 2.55, 1.32 and 1.28 per electron mass.
The relaxation and the bands in r²SCAN+rVV10 took 3509 s on 60 CPU cores (Intel(R) Xeon(R) Processor).
In our DFT code, on that code's own k-mesh, r²SCAN without rVV10 gives a gap of 2.63 eV and the hybrid with 30.6% exact exchange 4.83 eV. That share is 1/ε∞, with ε∞ = 3.27 from r²SCAN's linear response for F1-1, since this one's own ε∞ wasn't calculated. Adding the shift gives 4.83 eV.

S124, an ordered state of polymorph S5, has 45 atoms in the cell that was calculated.
Relaxed:
P1; a 9.099, b 9.403, c 15.776, α 101.0, β 95.6, γ 95.9
Cs 0.140 0.373 0.767
Cs 0.957 0.919 0.933
Cs 0.288 0.825 0.631
K 0.699 0.094 0.182
K 0.784 0.487 0.042
K 0.598 0.658 0.350
K 0.442 0.250 0.479
Hg 0.226 0.953 0.212
Hg 0.376 0.702 0.016
Hg 0.669 0.169 0.714
Hg 0.299 0.349 0.111
Hg 0.871 0.006 0.529
Hg 0.094 0.659 0.324
Hg 0.949 0.400 0.463
Hg 0.452 0.105 0.918
Hg 0.772 0.630 0.652
Au 0.632 0.593 0.824
Au 0.059 0.168 0.331
Cl 0.907 0.704 0.493
Cl 0.336 0.019 0.060
Cl 0.227 0.353 0.312
Cl 0.717 0.334 0.376
Cl 0.982 0.885 0.142
Cl 0.440 0.248 0.681
Cl 0.455 0.034 0.300
Cl 0.791 0.424 0.841
Cl 0.302 0.775 0.416
Cl 0.471 0.762 0.821
Cl 0.872 0.557 0.242
Cl 0.815 0.327 0.606
Cl 0.542 0.589 0.566
Cl 0.608 0.962 0.517
Cl 0.046 0.284 0.059
Cl 0.125 0.094 0.560
Cl 0.547 0.383 0.178
Cl 0.003 0.696 0.738
Cl 0.299 0.659 0.186
Cl 0.855 0.023 0.737
Cl 0.428 0.401 0.953
Cl 0.126 0.625 0.957
Cl 0.230 0.045 0.822
Cl 0.885 0.981 0.346
Cl 0.700 0.142 0.984
Cl 0.186 0.458 0.544
Cl 0.632 0.773 0.064
Cs has 8 or 10 Cl at 3.35–3.98 Å (uncounted ones from 4.05); K has 8 or 9 Cl at 3.11–3.81 Å; Hg has 2 or 4 Cl at 2.30–2.79 Å (uncounted ones from 2.80); Au has 2 Cl at 2.27–2.30 Å.
By those neighbours, the Cs polyhedra share edges and faces with one another and form chains; the K polyhedra share corners and edges with one another and form chains; no two Hg share an anion; no two Au share an anion. All the bonds between cations and anions together form a three-dimensional network.
Volume 29.08 Å³/atom. Energy +9.0 meV/atom above DFT's lowest, where the learned potential had +6.7 above its own lowest of these.
On the final k-mesh, 3×3×2, the largest force is 0.034 eV/Å.
The gap is 2.66 eV, and the smallest direct one 2.78 eV.
The valence top lies at k = (0.000, 0.333, 0.500) in the calculated cell's axes, and is 58% Cl p, 22% Hg d, 14% Au d and 3% Hg s. Its inverse masses along x, y and z are 0.43, 0.55 and 0.03 per electron mass.
The conduction bottom lies at k = (0.000, 0.000, 0.000) in the calculated cell's axes, and is 36% Hg s, 27% Cl p, 14% Hg d, 13% Cl s and 5% Au d. Its inverse masses along x, y and z are 2.86, 1.34 and 1.35 per electron mass.
The relaxation and the bands in r²SCAN+rVV10 took 3378 s on 60 CPU cores (Intel(R) Xeon(R) Processor).
In our DFT code, on that code's own k-mesh, r²SCAN without rVV10 gives a gap of 2.66 eV and the hybrid with 30.6% exact exchange 4.88 eV. That share is 1/ε∞, with ε∞ = 3.27 from r²SCAN's linear response for F1-1, since this one's own ε∞ wasn't calculated. Adding the shift gives 4.88 eV.

S127, an ordered state of polymorph S21, has 45 atoms in the cell that was calculated.
Relaxed:
P1; a 9.215, b 9.293, c 15.734, α 100.8, β 98.5, γ 94.4
Cs 0.871 0.523 0.055
Cs 0.145 0.374 0.764
Cs 0.292 0.810 0.629
K 0.701 0.114 0.189
K 0.576 0.679 0.335
K 0.022 0.956 0.929
K 0.457 0.248 0.473
Hg 0.633 0.372 0.761
Hg 0.243 0.952 0.203
Hg 0.406 0.717 0.024
Hg 0.339 0.358 0.077
Hg 0.835 0.040 0.564
Hg 0.049 0.869 0.383
Hg 0.942 0.411 0.449
Hg 0.506 0.097 0.913
Hg 0.774 0.660 0.640
Au 0.657 0.892 0.782
Au 0.068 0.443 0.286
Cl 0.896 0.719 0.494
Cl 0.369 0.037 0.061
Cl 0.240 0.281 0.293
Cl 0.899 0.610 0.271
Cl 0.997 0.932 0.131
Cl 0.841 0.515 0.842
Cl 0.472 0.997 0.298
Cl 0.808 0.086 0.760
Cl 0.267 0.762 0.407
Cl 0.431 0.232 0.671
Cl 0.865 0.024 0.361
Cl 0.811 0.348 0.605
Cl 0.538 0.585 0.557
Cl 0.584 0.957 0.522
Cl 0.109 0.292 0.985
Cl 0.092 0.085 0.582
Cl 0.570 0.410 0.167
Cl 0.000 0.749 0.732
Cl 0.267 0.641 0.165
Cl 0.508 0.705 0.809
Cl 0.489 0.402 0.926
Cl 0.177 0.671 0.932
Cl 0.273 0.037 0.823
Cl 0.701 0.351 0.369
Cl 0.747 0.124 0.995
Cl 0.181 0.438 0.531
Cl 0.641 0.777 0.107
Cs has 10 or 11 Cl at 3.30–3.94 Å; K has 8 or 9 Cl at 3.09–3.81 Å; Hg has 2 or 3 Cl at 2.31–2.82 Å (uncounted ones from 2.83); Au has 2 Cl at 2.28–2.30 Å.
By those neighbours, the Cs polyhedra share corners, edges and faces with one another and form sheets; the K polyhedra share corners and edges with one another and form sheets; no two Hg share an anion; no two Au share an anion. All the bonds between cations and anions together form a three-dimensional network.
Volume 28.91 Å³/atom. Energy +8.2 meV/atom above DFT's lowest, where the learned potential had +7.0 above its own lowest of these.
On the final k-mesh, 3×3×2, the largest force is 0.022 eV/Å.
The gap is 2.62 eV, and the smallest direct one 2.70 eV.
The valence top lies at k = (-0.333, 0.333, 0.500) in the calculated cell's axes, and is 46% Cl p, 34% Au d, 14% Hg d and 3% Au s. Its inverse masses along x, y and z are 0.28, 0.42 and 0.03 per electron mass.
The conduction bottom lies at k = (0.000, 0.000, 0.000) in the calculated cell's axes, and is 35% Hg s, 28% Cl p, 14% Hg d, 12% Cl s and 5% Au d. Its inverse masses along x, y and z are 2.51, 1.34 and 1.41 per electron mass.
The relaxation and the bands in r²SCAN+rVV10 took 63.27 CPU core-hours.
In our DFT code, on that code's own k-mesh, r²SCAN without rVV10 gives a gap of 2.66 eV and the hybrid with 30.6% exact exchange 4.87 eV. That share is 1/ε∞, with ε∞ = 3.27 from r²SCAN's linear response for F1-1, since this one's own ε∞ wasn't calculated. Adding the shift gives 4.83 eV.

S13, an ordered state, has 45 atoms in the cell that was calculated.
Relaxed:
P1; a 9.293, b 9.431, c 15.599, α 102.7, β 97.2, γ 94.3
Cs 0.721 0.138 0.160
Cs 0.138 0.367 0.772
Cs 0.449 0.267 0.479
K 0.909 0.573 0.060
K 0.573 0.725 0.310
K 0.018 0.951 0.920
K 0.242 0.801 0.626
Hg 0.220 0.957 0.193
Hg 0.393 0.691 0.018
Hg 0.685 0.175 0.725
Hg 0.287 0.342 0.112
Hg 0.881 0.001 0.526
Hg 0.074 0.649 0.336
Hg 0.966 0.395 0.482
Hg 0.461 0.087 0.897
Hg 0.768 0.649 0.667
Au 0.630 0.595 0.835
Au 0.051 0.129 0.326
Cl 0.916 0.693 0.503
Cl 0.352 0.027 0.045
Cl 0.182 0.335 0.313
Cl 0.755 0.294 0.381
Cl 0.984 0.914 0.107
Cl 0.455 0.253 0.702
Cl 0.451 0.020 0.282
Cl 0.803 0.442 0.858
Cl 0.295 0.752 0.424
Cl 0.449 0.741 0.822
Cl 0.856 0.538 0.247
Cl 0.810 0.338 0.618
Cl 0.538 0.636 0.587
Cl 0.626 0.960 0.503
Cl 0.046 0.278 0.037
Cl 0.130 0.081 0.562
Cl 0.500 0.398 0.218
Cl 0.004 0.699 0.746
Cl 0.236 0.657 0.179
Cl 0.876 0.029 0.733
Cl 0.421 0.382 0.966
Cl 0.151 0.658 0.947
Cl 0.234 0.033 0.803
Cl 0.911 0.923 0.333
Cl 0.716 0.104 0.937
Cl 0.194 0.465 0.571
Cl 0.627 0.749 0.100
Cs has 9 or 10 Cl at 3.36–4.03 Å (uncounted ones from 4.07); K has 7 or 8 Cl at 3.04–3.58 Å; Hg has 2 to 4 Cl at 2.32–2.82 Å (uncounted ones from 2.81); Au has 2 Cl at 2.27–2.29 Å.
By those neighbours, the Cs polyhedra share corners, edges and faces with one another and form chains; the K polyhedra share corners and edges with one another and form a three-dimensional network; the Hg polyhedra share corners with one another and form isolated groups; no two Au share an anion. All the bonds between cations and anions together form a three-dimensional network.
Volume 29.24 Å³/atom. Energy +5.2 meV/atom above DFT's lowest, where the learned potential had +1.8 above its own lowest of these.
On the final k-mesh, 3×3×2, the largest force is 0.021 eV/Å.
The gap is 2.67 eV, and the smallest direct one 2.72 eV.
The valence top lies at k = (-0.333, 0.333, 0.000) in the calculated cell's axes, and is 51% Au d, 42% Cl p and 5% Hg d. Its inverse masses along x, y and z are 0.17, 0.13 and 0.00 per electron mass.
The conduction bottom lies at k = (0.000, 0.000, 0.000) in the calculated cell's axes, and is 37% Hg s, 28% Cl p, 13% Hg d, 12% Cl s and 5% Au d. Its inverse masses along x, y and z are 2.36, 1.34 and 1.32 per electron mass.
The relaxation and the bands in r²SCAN+rVV10 took 89.92 CPU core-hours.
In our DFT code, on that code's own k-mesh, r²SCAN without rVV10 gives a gap of 2.68 eV and the hybrid with 30.6% exact exchange 5.01 eV. That share is 1/ε∞, with ε∞ = 3.27 from r²SCAN's linear response for F1-1, since this one's own ε∞ wasn't calculated. Adding the shift gives 5.00 eV.

S130, an ordered state of polymorph S12, has 45 atoms in the cell that was calculated.
Relaxed:
P1; a 9.221, b 9.377, c 15.560, α 100.2, β 97.0, γ 96.2
Cs 0.678 0.065 0.209
Cs 0.814 0.511 0.069
Cs 0.313 0.819 0.629
K 0.129 0.371 0.795
K 0.532 0.610 0.375
K 0.948 0.911 0.915
K 0.316 0.163 0.487
Hg 0.567 0.426 0.787
Hg 0.209 0.858 0.163
Hg 0.394 0.701 0.970
Hg 0.301 0.316 0.101
Hg 0.839 0.005 0.529
Hg 0.995 0.772 0.341
Hg 0.924 0.384 0.454
Hg 0.477 0.087 0.906
Hg 0.775 0.646 0.651
Au 0.748 0.129 0.702
Au 0.165 0.279 0.269
Cl 0.874 0.700 0.488
Cl 0.354 0.019 0.057
Cl 0.335 0.123 0.289
Cl 0.987 0.431 0.263
Cl 0.980 0.933 0.128
Cl 0.401 0.235 0.694
Cl 0.673 0.319 0.403
Cl 0.803 0.541 0.854
Cl 0.246 0.802 0.398
Cl 0.384 0.631 0.791
Cl 0.759 0.728 0.260
Cl 0.831 0.329 0.646
Cl 0.537 0.557 0.579
Cl 0.583 0.952 0.473
Cl 0.072 0.270 0.012
Cl 0.077 0.069 0.614
Cl 0.533 0.392 0.188
Cl 0.010 0.721 0.728
Cl 0.395 0.714 0.189
Cl 0.671 0.925 0.754
Cl 0.438 0.395 0.946
Cl 0.135 0.649 0.968
Cl 0.240 0.015 0.828
Cl 0.969 0.078 0.387
Cl 0.722 0.150 0.971
Cl 0.170 0.451 0.517
Cl 0.645 0.794 0.010
Cs has 10 or 11 Cl at 3.37–4.10 Å; K has 7 to 10 Cl at 3.07–3.84 Å (uncounted ones from 3.92); Hg has 2 or 3 Cl at 2.32–2.79 Å (uncounted ones from 2.80); Au has 2 Cl at 2.28–2.30 Å.
By those neighbours, the Cs polyhedra share faces with one another and form isolated groups and chains; the K polyhedra share edges and faces with one another and form chains; the Hg polyhedra share corners with one another and form isolated groups; no two Au share an anion. All the bonds between cations and anions together form a three-dimensional network.
Volume 28.95 Å³/atom. Energy +10.0 meV/atom above DFT's lowest, where the learned potential had +7.1 above its own lowest of these.
On the final k-mesh, 3×3×2, the largest force is 0.016 eV/Å.
The gap is 2.67 eV, and the smallest direct one 2.76 eV.
The valence top lies at k = (-0.333, 0.333, 0.000) in the calculated cell's axes, and is 40% Cl p, 34% Au d, 16% Hg d and 6% Au s. Its inverse masses along x, y and z are 0.24, 0.20 and 0.05 per electron mass.
The conduction bottom lies at k = (0.000, 0.000, 0.000) in the calculated cell's axes, and is 35% Hg s, 28% Cl p, 14% Hg d, 12% Cl s and 6% Au d. Its inverse masses along x, y and z are 2.82, 1.36 and 1.34 per electron mass.
The relaxation and the bands in r²SCAN+rVV10 took 4471 s on 60 CPU cores (Intel(R) Xeon(R) Processor).
In our DFT code, on that code's own k-mesh, r²SCAN without rVV10 gives a gap of 2.66 eV and the hybrid with 30.6% exact exchange 4.86 eV. That share is 1/ε∞, with ε∞ = 3.27 from r²SCAN's linear response for F1-1, since this one's own ε∞ wasn't calculated. Adding the shift gives 4.87 eV.

S14, an ordered state of polymorph S5, has 45 atoms in the cell that was calculated.
Its relaxation, from the learned potential's structure, with the volume in Å³/atom, the pressure in GPa, the largest force in eV/Å and the energy in meV/atom above the last step's:
29.101 +0.68 0.274 +2.57
28.523 +1.03 0.279 +2.87
28.978 +0.22 0.086 +0.26
28.895 +0.08 0.027 0.00
Relaxed:
P1; a 9.193, b 9.346, c 15.596, α 100.6, β 97.2, γ 94.4
Cs 0.142 0.373 0.766
Cs 0.593 0.676 0.337
Cs 0.279 0.813 0.632
K 0.702 0.085 0.180
K 0.780 0.468 0.039
K 0.007 0.943 0.930
K 0.446 0.249 0.475
Hg 0.225 0.951 0.203
Hg 0.385 0.699 0.016
Hg 0.671 0.175 0.718
Hg 0.303 0.343 0.095
Hg 0.869 0.003 0.532
Hg 0.090 0.651 0.322
Hg 0.949 0.387 0.462
Hg 0.471 0.095 0.911
Hg 0.772 0.633 0.652
Au 0.643 0.597 0.828
Au 0.065 0.155 0.328
Cl 0.910 0.699 0.497
Cl 0.348 0.018 0.054
Cl 0.228 0.338 0.306
Cl 0.717 0.314 0.375
Cl 0.984 0.905 0.124
Cl 0.443 0.255 0.680
Cl 0.455 0.020 0.292
Cl 0.805 0.426 0.843
Cl 0.278 0.802 0.415
Cl 0.476 0.763 0.826
Cl 0.884 0.514 0.239
Cl 0.817 0.330 0.608
Cl 0.542 0.590 0.565
Cl 0.610 0.966 0.521
Cl 0.059 0.284 0.026
Cl 0.118 0.094 0.564
Cl 0.545 0.371 0.171
Cl 0.997 0.704 0.744
Cl 0.270 0.647 0.180
Cl 0.859 0.028 0.746
Cl 0.442 0.396 0.943
Cl 0.141 0.649 0.947
Cl 0.240 0.046 0.820
Cl 0.899 0.967 0.342
Cl 0.719 0.113 0.977
Cl 0.188 0.451 0.539
Cl 0.629 0.752 0.089
Cs has 9 to 11 Cl at 3.36–4.09 Å (uncounted ones from 4.18); K has 7 to 9 Cl at 3.06–3.78 Å; Hg has 2 or 4 Cl at 2.30–2.81 Å (uncounted ones from 2.83); Au has 2 Cl at 2.27–2.30 Å.
By those neighbours, the Cs polyhedra share corners, edges and faces with one another and form sheets; the K polyhedra share corners and edges with one another and form sheets; no two Hg share an anion; no two Au share an anion. All the bonds between cations and anions together form a three-dimensional network.

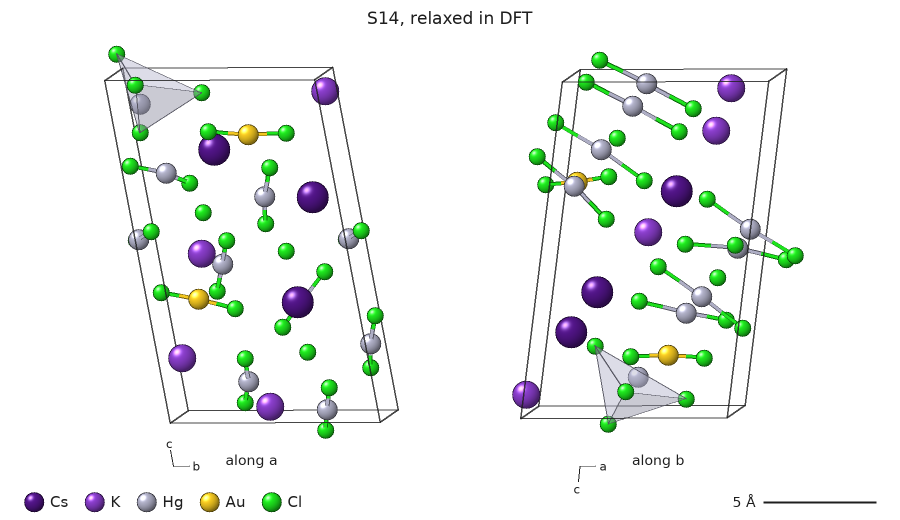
S14, relaxed in DFT, seen along a (left) and along b (right), with its conventional cell outlined. Polyhedra are drawn round Hg where four to nine neighbours enclose it, and the bonds of Cs and K are left out.

Volume 28.90 Å³/atom. Energy +3.6 meV/atom above DFT's lowest, where the learned potential had +1.9 above its own lowest of these.
On the final k-mesh, 3×3×2, the largest force is 0.030 eV/Å.
The gap is 2.65 eV, and the smallest direct one 2.73 eV.
The valence top lies at k = (-0.333, 0.333, 0.500) in the calculated cell's axes, and is 46% Cl p, 34% Au d, 14% Hg d and 3% Au s. Its inverse masses along x, y and z are 0.19, 0.38 and 0.08 per electron mass.
The conduction bottom lies at k = (0.000, 0.000, 0.000) in the calculated cell's axes, and is 36% Hg s, 28% Cl p, 14% Hg d, 12% Cl s and 6% Au d. Its inverse masses along x, y and z are 2.73, 1.35 and 1.35 per electron mass.
The relaxation and the bands in r²SCAN+rVV10 took 2546 s on 60 CPU cores (AMD EPYC).
In our DFT code, on that code's own k-mesh, r²SCAN without rVV10 gives a gap of 2.67 eV and the hybrid with 30.6% exact exchange 4.90 eV. That share is 1/ε∞, with ε∞ = 3.27 from r²SCAN's linear response for F1-1, since this one's own ε∞ wasn't calculated. Adding the shift gives 4.88 eV.
The density of states per eV and atom, smeared by 0.1 eV, against the energy in eV from the valence top. An orbital's share counts only what lies in the atoms' spheres. Energies with no states are left out. Columns: total, Cl p, Cs p, Cs d, Au d, Hg s, Hg p, Hg d.
-7.0: 0.05 0.00 0.01 0.00 0.00 0.00 0.00 0.02
-6.8: 0.40 0.04 0.05 0.00 0.00 0.00 0.00 0.20
-6.6: 0.70 0.06 0.13 0.00 0.00 0.01 0.00 0.33
-6.4: 1.29 0.07 0.50 0.00 0.00 0.01 0.00 0.43
-6.2: 1.34 0.05 0.70 0.00 0.00 0.00 0.00 0.33
-6.0: 1.02 0.03 0.17 0.00 0.00 0.00 0.00 0.65
-5.8: 2.01 0.04 0.07 0.00 0.00 0.00 0.00 1.57
-5.6: 2.24 0.04 0.03 0.00 0.01 0.00 0.00 1.81
-5.4: 1.85 0.03 0.01 0.00 0.01 0.00 0.00 1.54
-5.2: 0.93 0.01 0.00 0.00 0.01 0.00 0.00 0.78
-5.0: 0.27 0.02 0.00 0.00 0.03 0.00 0.00 0.15
-4.8: 0.31 0.06 0.01 0.00 0.07 0.00 0.00 0.05
-4.6: 0.04 0.01 0.00 0.00 0.01 0.00 0.00 0.01
-4.4: 0.08 0.01 0.00 0.00 0.00 0.01 0.00 0.01
-4.2: 0.34 0.05 0.00 0.00 0.01 0.05 0.00 0.05
-4.0: 0.38 0.06 0.00 0.00 0.01 0.05 0.00 0.06
-3.8: 0.37 0.06 0.00 0.00 0.02 0.05 0.00 0.05
-3.6: 0.46 0.07 0.00 0.00 0.03 0.06 0.00 0.06
-3.4: 0.38 0.07 0.00 0.00 0.06 0.03 0.01 0.04
-3.2: 0.58 0.14 0.00 0.00 0.10 0.02 0.02 0.03
-3.0: 0.79 0.21 0.00 0.00 0.10 0.02 0.04 0.03
-2.8: 0.73 0.22 0.00 0.00 0.06 0.01 0.04 0.02
-2.6: 0.88 0.29 0.00 0.00 0.03 0.01 0.04 0.02
-2.4: 0.94 0.31 0.01 0.00 0.03 0.01 0.04 0.02
-2.2: 0.90 0.29 0.01 0.00 0.04 0.01 0.02 0.03
-2.0: 1.02 0.32 0.01 0.00 0.08 0.01 0.02 0.03
-1.8: 1.31 0.39 0.01 0.00 0.19 0.01 0.01 0.05
-1.6: 1.47 0.48 0.01 0.00 0.14 0.01 0.01 0.06
-1.4: 1.63 0.55 0.01 0.00 0.16 0.00 0.01 0.08
-1.2: 1.70 0.60 0.01 0.00 0.14 0.00 0.01 0.08
-1.0: 1.68 0.63 0.01 0.00 0.08 0.00 0.01 0.07
-0.8: 1.52 0.57 0.01 0.00 0.07 0.01 0.01 0.06
-0.6: 0.88 0.32 0.00 0.00 0.05 0.01 0.01 0.06
-0.4: 0.67 0.21 0.00 0.00 0.12 0.01 0.00 0.04
-0.2: 0.72 0.20 0.00 0.00 0.17 0.01 0.00 0.05
0.0: 0.36 0.10 0.00 0.00 0.09 0.00 0.00 0.03
0.2: 0.02 0.00 0.00 0.00 0.00 0.00 0.00 0.00
2.6: 0.01 0.00 0.00 0.00 0.00 0.00 0.00 0.00
2.8: 0.05 0.01 0.00 0.00 0.00 0.01 0.00 0.00
3.0: 0.15 0.03 0.00 0.00 0.00 0.03 0.00 0.01
3.2: 0.24 0.05 0.00 0.00 0.00 0.05 0.00 0.02
3.4: 0.32 0.06 0.00 0.00 0.01 0.07 0.00 0.02
3.6: 0.40 0.08 0.00 0.00 0.01 0.09 0.00 0.02
3.8: 0.34 0.07 0.00 0.00 0.01 0.08 0.00 0.02
4.0: 0.30 0.06 0.00 0.00 0.00 0.07 0.00 0.01
4.2: 0.15 0.03 0.00 0.00 0.00 0.04 0.00 0.01
4.4: 0.04 0.01 0.00 0.00 0.00 0.01 0.00 0.00
4.6: 0.07 0.01 0.00 0.00 0.01 0.01 0.00 0.00
4.8: 0.16 0.02 0.00 0.00 0.01 0.01 0.01 0.00
5.0: 0.18 0.03 0.00 0.00 0.02 0.01 0.01 0.00
5.2: 0.07 0.01 0.00 0.00 0.00 0.00 0.01 0.00
5.4: 0.12 0.01 0.00 0.00 0.00 0.00 0.03 0.00
5.6: 0.18 0.01 0.00 0.00 0.00 0.01 0.04 0.00
5.8: 0.36 0.02 0.00 0.00 0.00 0.01 0.05 0.00
6.0: 0.28 0.02 0.00 0.00 0.00 0.01 0.04 0.00
6.2: 0.23 0.01 0.00 0.00 0.00 0.01 0.04 0.00
6.4: 0.36 0.02 0.00 0.01 0.00 0.01 0.07 0.00
6.6: 0.36 0.02 0.00 0.01 0.00 0.01 0.07 0.00
6.8: 0.34 0.02 0.00 0.01 0.00 0.01 0.07 0.00
7.0: 0.33 0.02 0.00 0.01 0.00 0.00 0.06 0.00
7.2: 0.49 0.03 0.00 0.03 0.00 0.01 0.06 0.00
7.4: 0.53 0.03 0.00 0.03 0.00 0.01 0.06 0.00
7.6: 0.61 0.03 0.00 0.04 0.00 0.00 0.07 0.00
7.8: 0.71 0.03 0.00 0.05 0.00 0.01 0.07 0.00
8.0: 0.75 0.03 0.00 0.07 0.00 0.00 0.06 0.00
8.2: 0.78 0.03 0.00 0.08 0.00 0.00 0.06 0.00
8.4: 0.72 0.03 0.00 0.07 0.00 0.00 0.05 0.00

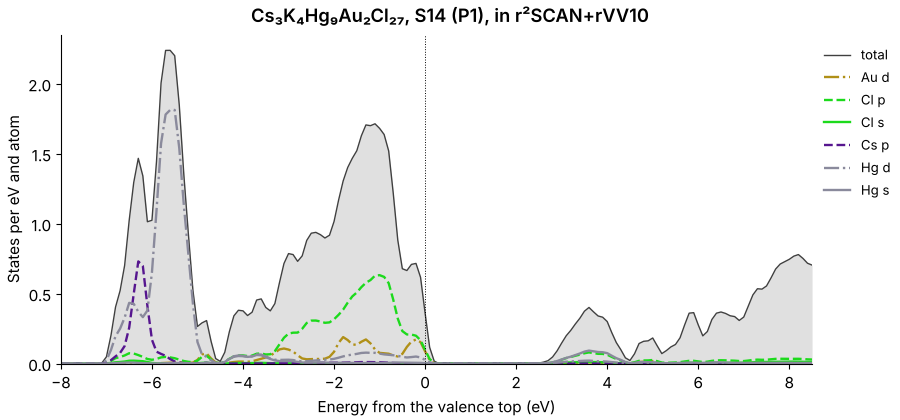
Density of states of S14, smeared by 0.1 eV. The gap on the k-mesh is 2.65 eV. The valence top has most weight on Cl p, and the conduction bottom on Hg s. No bands along a path were calculated for this cell of 45 atoms.

S17, an ordered state, has 45 atoms in the cell that was calculated.
Its relaxation, from the learned potential's structure, with the volume in Å³/atom, the pressure in GPa, the largest force in eV/Å and the energy in meV/atom above the last step's:
28.794 +0.69 0.274 +2.17
29.373 +0.37 0.267 +2.75
28.702 +0.12 0.028 +0.06
28.766 +0.04 0.018 0.00
Relaxed:
P1; a 9.174, b 9.207, c 15.868, α 98.5, β 101.5, γ 92.9
Cs 0.436 0.140 0.935
Cs 0.584 0.858 0.222
Cs 0.287 0.423 0.648
K 0.859 0.295 0.795
K 0.012 0.986 0.074
K 0.166 0.728 0.363
K 0.706 0.553 0.507
Hg 0.572 0.370 0.222
Hg 0.997 0.779 0.787
Hg 0.252 0.606 0.952
Hg 0.619 0.674 0.918
Hg 0.936 0.140 0.435
Hg 0.299 0.911 0.647
Hg 0.574 0.058 0.519
Hg 0.874 0.501 0.083
Hg 0.298 0.222 0.351
Au 0.077 0.358 0.218
Au 0.794 0.922 0.652
Cl 0.261 0.092 0.498
Cl 0.936 0.641 0.935
Cl 0.607 0.761 0.669
Cl 0.651 0.291 0.606
Cl 0.021 0.014 0.874
Cl 0.885 0.198 0.228
Cl 0.941 0.552 0.694
Cl 0.421 0.167 0.143
Cl 0.144 0.719 0.559
Cl 0.727 0.561 0.311
Cl 0.450 0.114 0.727
Cl 0.610 0.188 0.372
Cl 0.358 0.464 0.430
Cl 0.989 0.392 0.469
Cl 0.673 0.902 0.009
Cl 0.882 0.888 0.400
Cl 0.574 0.451 0.823
Cl 0.220 0.989 0.264
Cl 0.314 0.764 0.811
Cl 0.264 0.520 0.201
Cl 0.558 0.517 0.059
Cl 0.297 0.829 0.048
Cl 0.931 0.729 0.176
Cl 0.986 0.083 0.641
Cl 0.850 0.266 0.996
Cl 0.514 0.817 0.440
Cl 0.198 0.378 0.861
Cs has 10 or 11 Cl at 3.30–4.04 Å (uncounted ones from 4.09); K has 8 Cl at 3.10–3.66 Å; Hg has 2 or 3 Cl at 2.31–2.84 Å (uncounted ones from 2.84); Au has 2 Cl at 2.29 Å.
By those neighbours, the Cs polyhedra share corners and faces with one another and form chains; the K polyhedra share corners and edges with one another and form sheets; no two Hg share an anion; no two Au share an anion. All the bonds between cations and anions together form a three-dimensional network.

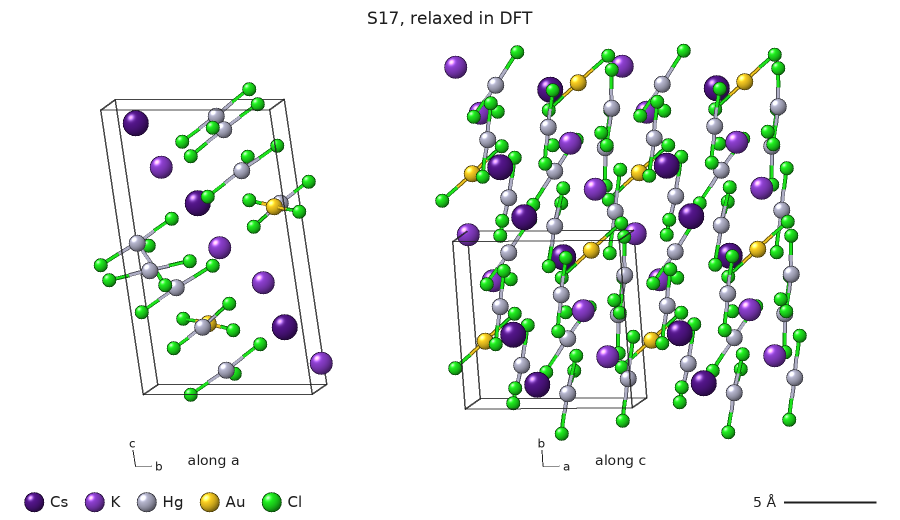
S17, relaxed in DFT, seen along a (left) and along c (right), with its conventional cell outlined. The bonds of Cs and K are left out.

Volume 28.77 Å³/atom. Energy +1.5 meV/atom above DFT's lowest, where the learned potential had +2.3 above its own lowest of these.
On the final k-mesh, 3×3×2, the largest force is 0.019 eV/Å.
The gap is 2.70 eV, and the smallest direct one 2.71 eV.
The valence top lies at k = (0.000, 0.333, 0.500) in the calculated cell's axes, and is 58% Cl p, 23% Hg d, 12% Au d and 4% Hg s. Its inverse masses along x, y and z are 0.35, 0.19 and 0.45 per electron mass.
The conduction bottom lies at k = (0.000, 0.000, 0.000) in the calculated cell's axes, and is 36% Hg s, 28% Cl p, 15% Hg d, 12% Cl s and 6% Au d. Its inverse masses along x, y and z are 2.56, 1.34 and 1.60 per electron mass.
The relaxation and the bands in r²SCAN+rVV10 took 3174 s on 60 CPU cores (Intel(R) Xeon(R) Processor).
In our DFT code, on that code's own k-mesh, r²SCAN without rVV10 gives a gap of 2.72 eV and the hybrid with 30.6% exact exchange 4.92 eV. That share is 1/ε∞, with ε∞ = 3.27 from r²SCAN's linear response for F1-1, since this one's own ε∞ wasn't calculated. Adding the shift gives 4.89 eV.
The density of states per eV and atom, smeared by 0.1 eV, against the energy in eV from the valence top. An orbital's share counts only what lies in the atoms' spheres. Energies with no states are left out. Columns: total, Cl p, Cs p, Cs d, Au d, Hg s, Hg p, Hg d.
-7.0: 0.02 0.00 0.00 0.00 0.00 0.00 0.00 0.01
-6.8: 0.29 0.03 0.04 0.00 0.00 0.00 0.00 0.14
-6.6: 0.66 0.06 0.06 0.00 0.00 0.01 0.00 0.34
-6.4: 0.98 0.08 0.15 0.00 0.00 0.01 0.00 0.50
-6.2: 1.35 0.04 0.78 0.00 0.00 0.00 0.00 0.26
-6.0: 0.87 0.02 0.44 0.00 0.00 0.00 0.00 0.25
-5.8: 2.08 0.04 0.10 0.00 0.00 0.00 0.00 1.61
-5.6: 2.45 0.04 0.08 0.00 0.01 0.00 0.00 1.95
-5.4: 1.89 0.02 0.01 0.00 0.01 0.00 0.00 1.58
-5.2: 1.32 0.01 0.00 0.00 0.00 0.00 0.00 1.15
-5.0: 0.09 0.00 0.00 0.00 0.00 0.00 0.00 0.08
-4.8: 0.22 0.04 0.00 0.00 0.07 0.00 0.00 0.02
-4.6: 0.21 0.04 0.00 0.00 0.06 0.00 0.00 0.02
-4.4: 0.01 0.00 0.00 0.00 0.00 0.00 0.00 0.00
-4.2: 0.18 0.02 0.00 0.00 0.00 0.03 0.00 0.03
-4.0: 0.45 0.06 0.00 0.00 0.01 0.07 0.00 0.07
-3.8: 0.39 0.06 0.00 0.00 0.01 0.06 0.00 0.06
-3.6: 0.43 0.06 0.00 0.00 0.02 0.06 0.00 0.06
-3.4: 0.36 0.06 0.00 0.00 0.04 0.03 0.01 0.04
-3.2: 0.62 0.13 0.00 0.00 0.14 0.02 0.02 0.03
-3.0: 0.78 0.19 0.00 0.00 0.14 0.02 0.03 0.03
-2.8: 0.62 0.18 0.00 0.00 0.07 0.02 0.03 0.02
-2.6: 0.68 0.22 0.00 0.00 0.03 0.01 0.04 0.01
-2.4: 1.00 0.33 0.01 0.00 0.03 0.01 0.05 0.02
-2.2: 1.03 0.34 0.01 0.00 0.03 0.01 0.03 0.03
-2.0: 0.99 0.32 0.01 0.00 0.05 0.01 0.02 0.03
-1.8: 1.22 0.35 0.01 0.00 0.20 0.00 0.01 0.05
-1.6: 1.49 0.41 0.01 0.00 0.32 0.00 0.01 0.06
-1.4: 1.48 0.49 0.01 0.00 0.14 0.00 0.01 0.06
-1.2: 1.33 0.49 0.01 0.00 0.05 0.00 0.01 0.06
-1.0: 1.80 0.69 0.01 0.00 0.05 0.00 0.01 0.08
-0.8: 1.87 0.73 0.01 0.00 0.04 0.00 0.01 0.07
-0.6: 1.14 0.43 0.00 0.00 0.04 0.01 0.01 0.06
-0.4: 0.50 0.17 0.00 0.00 0.04 0.01 0.00 0.04
-0.2: 0.87 0.26 0.00 0.00 0.20 0.01 0.00 0.05
0.0: 0.52 0.15 0.00 0.00 0.11 0.01 0.00 0.04
0.2: 0.03 0.01 0.00 0.00 0.00 0.00 0.00 0.00
2.6: 0.01 0.00 0.00 0.00 0.00 0.00 0.00 0.00
2.8: 0.03 0.00 0.00 0.00 0.00 0.01 0.00 0.00
3.0: 0.13 0.02 0.00 0.00 0.00 0.03 0.00 0.01
3.2: 0.24 0.05 0.00 0.00 0.00 0.05 0.00 0.02
3.4: 0.30 0.06 0.00 0.00 0.00 0.06 0.00 0.02
3.6: 0.38 0.07 0.00 0.00 0.01 0.08 0.00 0.02
3.8: 0.37 0.07 0.00 0.00 0.01 0.09 0.01 0.02
4.0: 0.19 0.04 0.00 0.00 0.00 0.05 0.00 0.01
4.2: 0.19 0.04 0.00 0.00 0.00 0.05 0.00 0.01
4.4: 0.14 0.03 0.00 0.00 0.00 0.03 0.00 0.01
4.6: 0.07 0.01 0.00 0.00 0.00 0.01 0.00 0.00
4.8: 0.15 0.02 0.00 0.00 0.01 0.01 0.01 0.00
5.0: 0.19 0.03 0.00 0.00 0.02 0.01 0.01 0.00
5.2: 0.09 0.01 0.00 0.00 0.01 0.01 0.01 0.00
5.4: 0.07 0.00 0.00 0.00 0.00 0.00 0.02 0.00
5.6: 0.19 0.01 0.00 0.00 0.00 0.01 0.04 0.00
5.8: 0.36 0.02 0.00 0.00 0.00 0.01 0.06 0.00
6.0: 0.39 0.02 0.00 0.00 0.00 0.01 0.05 0.00
6.2: 0.31 0.02 0.00 0.00 0.00 0.01 0.07 0.00
6.4: 0.29 0.02 0.00 0.00 0.00 0.01 0.07 0.00
6.6: 0.26 0.02 0.00 0.00 0.00 0.01 0.06 0.00
6.8: 0.27 0.01 0.00 0.01 0.00 0.01 0.06 0.00
7.0: 0.34 0.02 0.00 0.02 0.00 0.01 0.06 0.00
7.2: 0.26 0.01 0.00 0.01 0.00 0.00 0.05 0.00
7.4: 0.45 0.02 0.00 0.02 0.00 0.01 0.07 0.00
7.6: 0.62 0.03 0.00 0.04 0.00 0.01 0.07 0.00
7.8: 0.68 0.03 0.00 0.05 0.00 0.01 0.07 0.00
8.0: 0.67 0.03 0.00 0.06 0.00 0.00 0.05 0.00
8.2: 0.77 0.03 0.00 0.08 0.00 0.01 0.06 0.00
8.4: 0.71 0.03 0.00 0.08 0.00 0.00 0.05 0.00
8.6: 0.73 0.03 0.00 0.08 0.00 0.00 0.05 0.00

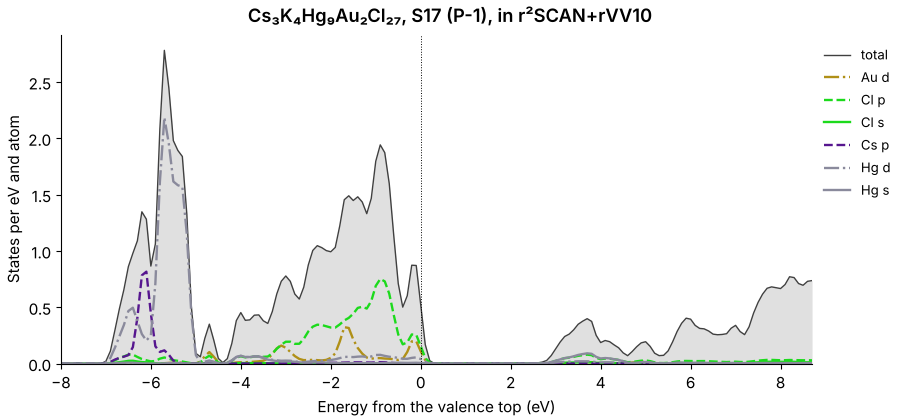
Density of states of S17, smeared by 0.1 eV. The gap on the k-mesh is 2.70 eV. The valence top has most weight on Cl p, and the conduction bottom on Hg s. No bands along a path were calculated for this cell of 45 atoms.

S172, an ordered state, has 45 atoms in the cell that was calculated.
Relaxed:
P1; a 9.124, b 9.293, c 15.789, α 100.7, β 96.3, γ 95.0
Cs 0.729 0.119 0.187
Cs 0.889 0.536 0.063
Cs 0.128 0.366 0.770
K 0.584 0.680 0.351
K 0.000 0.948 0.922
K 0.280 0.795 0.631
K 0.453 0.255 0.479
Hg 0.620 0.383 0.767
Hg 0.253 0.952 0.199
Hg 0.406 0.715 0.997
Hg 0.345 0.362 0.087
Hg 0.841 0.040 0.570
Hg 0.076 0.877 0.397
Hg 0.946 0.417 0.455
Hg 0.497 0.098 0.906
Hg 0.774 0.657 0.641
Au 0.638 0.879 0.773
Au 0.076 0.455 0.290
Cl 0.892 0.721 0.495
Cl 0.379 0.040 0.061
Cl 0.242 0.287 0.295
Cl 0.916 0.630 0.277
Cl 0.009 0.927 0.125
Cl 0.823 0.527 0.848
Cl 0.462 0.997 0.307
Cl 0.802 0.070 0.757
Cl 0.276 0.747 0.427
Cl 0.428 0.235 0.677
Cl 0.907 0.045 0.374
Cl 0.808 0.346 0.609
Cl 0.533 0.595 0.563
Cl 0.588 0.965 0.523
Cl 0.110 0.278 0.006
Cl 0.103 0.067 0.594
Cl 0.579 0.436 0.170
Cl 0.004 0.735 0.727
Cl 0.288 0.656 0.158
Cl 0.472 0.691 0.790
Cl 0.460 0.401 0.925
Cl 0.157 0.668 0.934
Cl 0.268 0.020 0.819
Cl 0.705 0.360 0.377
Cl 0.742 0.157 0.976
Cl 0.178 0.441 0.541
Cl 0.658 0.789 0.037
Cs has 8 to 11 Cl at 3.31–3.97 Å; K has 7 to 9 Cl at 3.11–3.81 Å (uncounted ones from 3.82); Hg has 2 to 4 Cl at 2.30–2.80 Å (uncounted ones from 2.83); Au has 2 Cl at 2.27–2.30 Å.
By those neighbours, the Cs polyhedra share edges and faces with one another and form chains; the K polyhedra share edges with one another and form chains; no two Hg share an anion; no two Au share an anion. All the bonds between cations and anions together form a three-dimensional network.
Volume 28.87 Å³/atom. Energy +9.7 meV/atom above DFT's lowest, where the learned potential had +8.4 above its own lowest of these.
On the final k-mesh, 3×3×2, the largest force is 0.022 eV/Å.
The gap is 2.60 eV, and the smallest direct one 2.72 eV.
The valence top lies at k = (0.000, 0.333, 0.500) in the calculated cell's axes, and is 57% Cl p, 21% Hg d and 17% Au d. Its inverse masses along x, y and z are 0.39, 0.51 and 0.04 per electron mass.
The conduction bottom lies at k = (0.000, 0.000, 0.000) in the calculated cell's axes, and is 35% Hg s, 28% Cl p, 14% Hg d, 12% Cl s and 6% Au d. Its inverse masses along x, y and z are 2.62, 1.38 and 1.35 per electron mass.
The relaxation and the bands in r²SCAN+rVV10 took 64.82 CPU core-hours.
In our DFT code, on that code's own k-mesh, r²SCAN without rVV10 gives a gap of 2.60 eV and the hybrid with 30.6% exact exchange 4.82 eV. That share is 1/ε∞, with ε∞ = 3.27 from r²SCAN's linear response for F1-1, since this one's own ε∞ wasn't calculated. Adding the shift gives 4.82 eV.

S2, an ordered state, has 45 atoms in the cell that was calculated.
Its relaxation, from the learned potential's structure, with the volume in Å³/atom, the pressure in GPa, the largest force in eV/Å and the energy in meV/atom above the last step's:
29.125 +0.68 0.271 +2.64
29.711 +0.37 0.268 +3.39
29.003 +0.30 0.098 +0.45
29.019 -0.02 0.056 +0.34
29.043 +0.02 0.043 +0.03
28.984 +0.09 0.060 +0.09
28.990 +0.07 0.036 0.00
Relaxed:
P1; a 9.261, b 9.395, c 15.489, α 101.3, β 97.4, γ 93.9
Cs 0.132 0.371 0.769
Cs 0.589 0.684 0.336
Cs 0.283 0.806 0.630
K 0.700 0.096 0.184
K 0.802 0.475 0.050
K 0.023 0.963 0.937
K 0.474 0.260 0.476
Hg 0.637 0.384 0.771
Hg 0.246 0.960 0.205
Hg 0.416 0.716 0.013
Hg 0.323 0.361 0.089
Hg 0.837 0.047 0.568
Hg 0.044 0.867 0.379
Hg 0.961 0.410 0.446
Hg 0.495 0.097 0.912
Hg 0.770 0.661 0.639
Au 0.660 0.899 0.781
Au 0.082 0.450 0.275
Cl 0.911 0.715 0.495
Cl 0.367 0.035 0.060
Cl 0.254 0.293 0.294
Cl 0.915 0.611 0.248
Cl 0.001 0.942 0.139
Cl 0.839 0.512 0.863
Cl 0.472 0.014 0.301
Cl 0.810 0.092 0.764
Cl 0.266 0.771 0.406
Cl 0.436 0.256 0.677
Cl 0.853 0.012 0.360
Cl 0.810 0.355 0.608
Cl 0.540 0.594 0.551
Cl 0.588 0.969 0.532
Cl 0.086 0.307 0.010
Cl 0.092 0.087 0.580
Cl 0.564 0.388 0.165
Cl 0.987 0.741 0.737
Cl 0.290 0.660 0.162
Cl 0.514 0.709 0.805
Cl 0.473 0.399 0.930
Cl 0.186 0.682 0.926
Cl 0.263 0.044 0.823
Cl 0.726 0.346 0.364
Cl 0.737 0.127 0.991
Cl 0.190 0.437 0.533
Cl 0.658 0.766 0.086
Cs has 9 to 11 Cl at 3.38–3.97 Å; K has 7 or 8 Cl at 3.04–3.58 Å; Hg has 2 or 3 Cl at 2.31–2.82 Å (uncounted ones from 2.83); Au has 2 Cl at 2.27–2.30 Å.
By those neighbours, the Cs polyhedra share corners, edges and faces with one another and form sheets; the K polyhedra share corners and edges with one another and form sheets; no two Hg share an anion; no two Au share an anion. All the bonds between cations and anions together form a three-dimensional network.

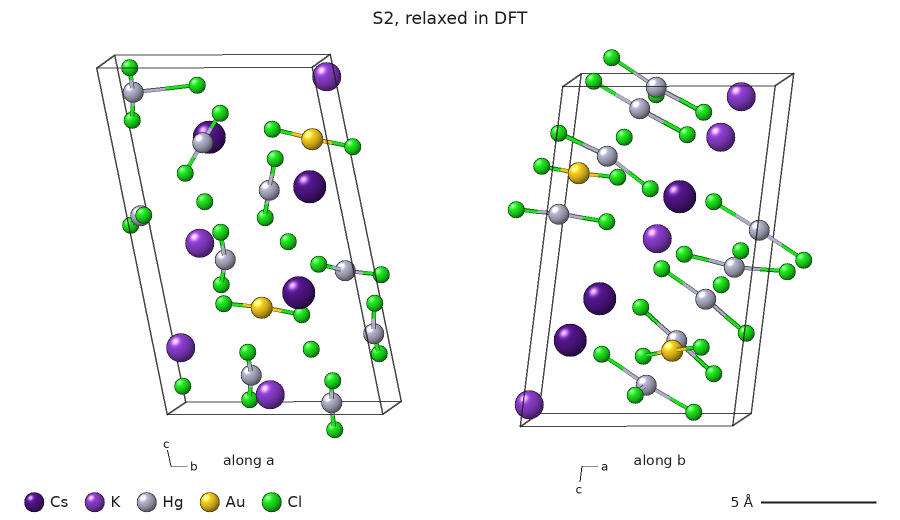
S2, relaxed in DFT, seen along a (left) and along b (right), with its conventional cell outlined. The bonds of Cs and K are left out.

Volume 28.99 Å³/atom. Energy +2.2 meV/atom above DFT's lowest, where the learned potential had 0.0 above its own lowest of these.
On the final k-mesh, 3×3×2, the largest force is 0.035 eV/Å.
The gap is 2.63 eV, and the smallest direct one 2.70 eV.
The valence top lies at k = (-0.333, 0.333, 0.500) in the calculated cell's axes, and is 44% Cl p, 39% Au d and 12% Hg d. Its inverse masses along x, y and z are 0.23, 0.32 and 0.04 per electron mass.
The conduction bottom lies at k = (0.000, 0.000, 0.000) in the calculated cell's axes, and is 36% Hg s, 28% Cl p, 14% Hg d, 12% Cl s and 6% Au d. Its inverse masses along x, y and z are 2.45, 1.32 and 1.28 per electron mass.
The relaxation and the bands in r²SCAN+rVV10 took 65.67 CPU core-hours.
In our DFT code, on that code's own k-mesh, r²SCAN without rVV10 gives a gap of 2.65 eV and the hybrid with 30.6% exact exchange 4.90 eV. That share is 1/ε∞, with ε∞ = 3.27 from r²SCAN's linear response for F1-1, since this one's own ε∞ wasn't calculated. Adding the shift gives 4.88 eV.
The density of states per eV and atom, smeared by 0.1 eV, against the energy in eV from the valence top. An orbital's share counts only what lies in the atoms' spheres. Energies with no states are left out. Columns: total, Cl p, Cs p, Au d, Hg s, Hg d.
-7.0: 0.07 0.01 0.01 0.00 0.00 0.04
-6.8: 0.48 0.04 0.06 0.00 0.01 0.23
-6.6: 0.81 0.07 0.13 0.00 0.01 0.39
-6.4: 1.27 0.06 0.54 0.00 0.01 0.39
-6.2: 1.25 0.04 0.65 0.00 0.00 0.32
-6.0: 1.19 0.03 0.17 0.00 0.00 0.79
-5.8: 2.13 0.04 0.08 0.00 0.00 1.68
-5.6: 2.16 0.04 0.03 0.01 0.00 1.77
-5.4: 1.72 0.02 0.01 0.01 0.00 1.45
-5.2: 0.80 0.01 0.00 0.01 0.00 0.67
-5.0: 0.24 0.02 0.00 0.03 0.00 0.12
-4.8: 0.26 0.05 0.00 0.06 0.00 0.03
-4.6: 0.06 0.01 0.00 0.01 0.00 0.01
-4.4: 0.10 0.02 0.00 0.00 0.02 0.02
-4.2: 0.34 0.05 0.00 0.01 0.05 0.05
-4.0: 0.35 0.05 0.00 0.01 0.05 0.05
-3.8: 0.41 0.06 0.00 0.02 0.06 0.06
-3.6: 0.45 0.07 0.00 0.04 0.06 0.06
-3.4: 0.35 0.06 0.00 0.05 0.03 0.03
-3.2: 0.60 0.14 0.00 0.10 0.02 0.03
-3.0: 0.82 0.23 0.01 0.10 0.01 0.02
-2.8: 0.86 0.27 0.00 0.07 0.01 0.02
-2.6: 0.90 0.29 0.01 0.04 0.01 0.02
-2.4: 0.87 0.28 0.01 0.03 0.01 0.02
-2.2: 0.89 0.29 0.01 0.04 0.01 0.03
-2.0: 1.04 0.33 0.01 0.09 0.01 0.03
-1.8: 1.34 0.41 0.01 0.18 0.01 0.05
-1.6: 1.53 0.50 0.01 0.14 0.00 0.07
-1.4: 1.60 0.55 0.01 0.14 0.00 0.07
-1.2: 1.80 0.64 0.01 0.14 0.00 0.08
-1.0: 1.70 0.64 0.01 0.08 0.00 0.07
-0.8: 1.29 0.49 0.00 0.06 0.01 0.06
-0.6: 0.81 0.29 0.00 0.06 0.01 0.05
-0.4: 0.67 0.20 0.00 0.12 0.01 0.05
-0.2: 0.65 0.18 0.00 0.16 0.00 0.04
0.0: 0.38 0.10 0.00 0.10 0.00 0.02
0.2: 0.02 0.01 0.00 0.00 0.00 0.00
2.6: 0.01 0.00 0.00 0.00 0.00 0.00
2.8: 0.06 0.01 0.00 0.00 0.01 0.00
3.0: 0.18 0.03 0.00 0.00 0.04 0.01
3.2: 0.24 0.05 0.00 0.00 0.05 0.02
3.4: 0.36 0.07 0.00 0.01 0.08 0.02
3.6: 0.38 0.08 0.00 0.01 0.09 0.02
3.8: 0.33 0.07 0.00 0.00 0.08 0.02
4.0: 0.28 0.06 0.00 0.00 0.07 0.01
4.2: 0.14 0.03 0.00 0.00 0.04 0.01
4.4: 0.02 0.00 0.00 0.00 0.01 0.00
4.6: 0.09 0.01 0.00 0.01 0.01 0.00
4.8: 0.13 0.02 0.00 0.01 0.01 0.00
5.0: 0.18 0.02 0.00 0.02 0.01 0.00
5.2: 0.10 0.01 0.00 0.01 0.00 0.00
5.4: 0.11 0.01 0.00 0.00 0.00 0.00
5.6: 0.22 0.01 0.00 0.00 0.01 0.00
5.8: 0.34 0.02 0.00 0.00 0.01 0.00
6.0: 0.29 0.02 0.00 0.00 0.01 0.00

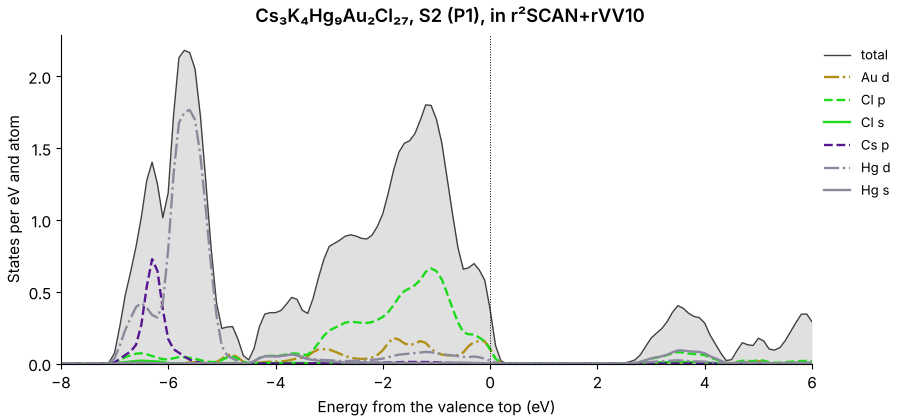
Density of states of S2, smeared by 0.1 eV. The gap on the k-mesh is 2.63 eV. The valence top has most weight on Cl p, and the conduction bottom on Hg s. No bands along a path were calculated for this cell of 45 atoms.

S20, an ordered state of polymorph S7, has 45 atoms in the cell that was calculated.
Relaxed:
P1; a 9.192, b 9.340, c 15.656, α 100.9, β 96.7, γ 94.4
Cs 0.727 0.118 0.187
Cs 0.119 0.359 0.775
Cs 0.597 0.690 0.346
K 0.929 0.582 0.074
K 0.028 0.960 0.924
K 0.250 0.790 0.633
K 0.462 0.274 0.498
Hg 0.599 0.546 0.842
Hg 0.235 0.974 0.204
Hg 0.390 0.710 0.027
Hg 0.311 0.343 0.101
Hg 0.878 0.031 0.552
Hg 0.100 0.666 0.346
Hg 0.950 0.395 0.479
Hg 0.501 0.096 0.885
Hg 0.781 0.657 0.651
Au 0.634 0.149 0.729
Au 0.091 0.176 0.342
Cl 0.921 0.708 0.506
Cl 0.362 0.028 0.054
Cl 0.245 0.367 0.321
Cl 0.720 0.335 0.390
Cl 0.000 0.925 0.119
Cl 0.461 0.307 0.705
Cl 0.451 0.036 0.306
Cl 0.812 0.440 0.881
Cl 0.294 0.804 0.439
Cl 0.443 0.722 0.815
Cl 0.896 0.533 0.257
Cl 0.813 0.346 0.620
Cl 0.541 0.625 0.576
Cl 0.624 0.988 0.514
Cl 0.065 0.285 0.040
Cl 0.132 0.085 0.589
Cl 0.550 0.411 0.171
Cl 0.001 0.701 0.749
Cl 0.261 0.667 0.185
Cl 0.817 0.000 0.742
Cl 0.427 0.392 0.940
Cl 0.150 0.661 0.951
Cl 0.261 0.032 0.807
Cl 0.938 0.979 0.356
Cl 0.730 0.098 0.968
Cl 0.191 0.452 0.556
Cl 0.640 0.749 0.083
Cs has 9 or 10 Cl at 3.32–4.09 Å (uncounted ones from 4.18); K has 7 or 8 Cl at 3.02–3.51 Å; Hg has 2 or 3 Cl at 2.30–2.75 Å (uncounted ones from 2.82); Au has 2 Cl at 2.29–2.30 Å.
By those neighbours, the Cs polyhedra share edges and faces with one another and form isolated groups and chains; the K polyhedra share corners and edges with one another and form chains; no two Hg share an anion; no two Au share an anion. All the bonds between cations and anions together form a three-dimensional network.
Volume 28.98 Å³/atom. Energy +4.1 meV/atom above DFT's lowest, where the learned potential had +2.5 above its own lowest of these.
On the final k-mesh, 3×3×2, the largest force is 0.011 eV/Å.
The gap is 2.52 eV, and the smallest direct one 2.56 eV.
The valence top lies at k = (0.000, 0.333, 0.500) in the calculated cell's axes, and is 41% Au d, 34% Cl p, 12% Hg d and 10% Au s. Its inverse masses along x, y and z are 0.26, 0.05 and 0.27 per electron mass.
The conduction bottom lies at k = (0.000, 0.000, 0.000) in the calculated cell's axes, and is 35% Hg s, 28% Cl p, 14% Hg d, 12% Cl s and 6% Au d. Its inverse masses along x, y and z are 2.51, 1.31 and 1.19 per electron mass.
The relaxation and the bands in r²SCAN+rVV10 took 71.22 CPU core-hours.
In our DFT code, on that code's own k-mesh, r²SCAN without rVV10 gives a gap of 2.55 eV and the hybrid with 30.6% exact exchange 4.72 eV. That share is 1/ε∞, with ε∞ = 3.27 from r²SCAN's linear response for F1-1, since this one's own ε∞ wasn't calculated. Adding the shift gives 4.69 eV.

S21, an ordered state, has 45 atoms in the cell that was calculated.
Relaxed:
P1; a 9.220, b 9.296, c 15.746, α 100.9, β 98.4, γ 94.7
Cs 0.868 0.524 0.051
Cs 0.135 0.377 0.761
Cs 0.564 0.676 0.336
K 0.697 0.109 0.184
K 0.019 0.958 0.919
K 0.276 0.799 0.627
K 0.462 0.261 0.475
Hg 0.622 0.396 0.762
Hg 0.233 0.964 0.198
Hg 0.400 0.721 0.022
Hg 0.336 0.360 0.071
Hg 0.836 0.043 0.568
Hg 0.044 0.876 0.389
Hg 0.944 0.413 0.449
Hg 0.501 0.099 0.906
Hg 0.772 0.667 0.640
Au 0.647 0.896 0.773
Au 0.076 0.455 0.286
Cl 0.892 0.716 0.493
Cl 0.363 0.037 0.055
Cl 0.250 0.296 0.295
Cl 0.907 0.618 0.268
Cl 0.990 0.939 0.124
Cl 0.833 0.539 0.840
Cl 0.458 0.009 0.296
Cl 0.807 0.092 0.761
Cl 0.264 0.780 0.425
Cl 0.427 0.247 0.670
Cl 0.858 0.024 0.360
Cl 0.807 0.354 0.602
Cl 0.529 0.601 0.562
Cl 0.584 0.971 0.528
Cl 0.106 0.293 0.980
Cl 0.095 0.074 0.586
Cl 0.570 0.402 0.158
Cl 0.006 0.752 0.725
Cl 0.256 0.644 0.159
Cl 0.486 0.709 0.793
Cl 0.484 0.405 0.921
Cl 0.174 0.675 0.927
Cl 0.274 0.035 0.811
Cl 0.707 0.344 0.364
Cl 0.740 0.123 0.990
Cl 0.180 0.445 0.535
Cl 0.635 0.774 0.106
Cs has 10 or 11 Cl at 3.31–4.03 Å; K has 7 or 8 Cl at 3.09–3.49 Å; Hg has 2 or 3 Cl at 2.30–2.79 Å (uncounted ones from 2.84); Au has 2 Cl at 2.27–2.30 Å.
By those neighbours, the Cs polyhedra share corners and faces with one another and form chains; the K polyhedra share corners and edges with one another and form sheets; no two Hg share an anion; no two Au share an anion. All the bonds between cations and anions together form a three-dimensional network.
Volume 28.95 Å³/atom. Energy +3.7 meV/atom above DFT's lowest, where the learned potential had +2.5 above its own lowest of these.
On the final k-mesh, 3×3×2, the largest force is 0.030 eV/Å.
The gap is 2.64 eV, and the smallest direct one 2.67 eV.
The valence top lies at k = (-0.333, 0.333, 0.500) in the calculated cell's axes, and is 41% Cl p, 38% Au d, 12% Hg d and 6% Au s. Its inverse masses along x, y and z are 0.17, 0.23 and 0.01 per electron mass.
The conduction bottom lies at k = (0.000, 0.000, 0.000) in the calculated cell's axes, and is 35% Hg s, 28% Cl p, 14% Hg d, 12% Cl s and 6% Au d. Its inverse masses along x, y and z are 2.49, 1.31 and 1.38 per electron mass.
The relaxation and the bands in r²SCAN+rVV10 took 5269 s on 60 CPU cores (Intel(R) Xeon(R) Processor).
In our DFT code, on that code's own k-mesh, r²SCAN without rVV10 gives a gap of 2.66 eV and the hybrid with 30.6% exact exchange 4.85 eV. That share is 1/ε∞, with ε∞ = 3.27 from r²SCAN's linear response for F1-1, since this one's own ε∞ wasn't calculated. Adding the shift gives 4.83 eV.

S28, an ordered state of polymorph S12, has 45 atoms in the cell that was calculated.
Relaxed:
P1; a 9.228, b 9.404, c 15.507, α 99.9, β 97.7, γ 94.9
Cs 0.694 0.027 0.201
Cs 0.125 0.325 0.780
Cs 0.988 0.882 0.923
K 0.855 0.477 0.079
K 0.532 0.603 0.359
K 0.260 0.763 0.619
K 0.479 0.230 0.503
Hg 0.596 0.521 0.829
Hg 0.240 0.960 0.205
Hg 0.409 0.686 0.021
Hg 0.323 0.308 0.090
Hg 0.874 0.002 0.535
Hg 0.039 0.733 0.343
Hg 0.956 0.380 0.468
Hg 0.498 0.070 0.891
Hg 0.790 0.611 0.642
Au 0.625 0.101 0.719
Au 0.073 0.268 0.301
Cl 0.925 0.688 0.501
Cl 0.360 0.993 0.046
Cl 0.142 0.466 0.243
Cl 0.720 0.337 0.379
Cl 0.004 0.846 0.139
Cl 0.460 0.266 0.701
Cl 0.398 0.154 0.298
Cl 0.821 0.437 0.867
Cl 0.279 0.804 0.417
Cl 0.407 0.662 0.796
Cl 0.801 0.676 0.265
Cl 0.818 0.304 0.607
Cl 0.546 0.587 0.570
Cl 0.636 0.945 0.457
Cl 0.079 0.241 0.023
Cl 0.122 0.055 0.596
Cl 0.556 0.387 0.170
Cl 0.021 0.654 0.732
Cl 0.414 0.746 0.202
Cl 0.796 0.941 0.723
Cl 0.446 0.365 0.936
Cl 0.158 0.595 0.980
Cl 0.268 0.990 0.804
Cl 0.008 0.068 0.361
Cl 0.728 0.116 0.981
Cl 0.203 0.422 0.539
Cl 0.666 0.731 0.018
Cs has 9 or 10 Cl at 3.41–4.04 Å (uncounted ones from 4.13); K has 7 to 9 Cl at 3.07–3.55 Å; Hg has 2 or 3 Cl at 2.33–2.82 Å (uncounted ones from 2.82); Au has 2 Cl at 2.28–2.30 Å.
By those neighbours, the Cs polyhedra share corners, edges and faces with one another and form sheets; the K polyhedra share corners and edges with one another and form chains; the Hg polyhedra share corners with one another and form isolated groups; no two Au share an anion. All the bonds between cations and anions together form a three-dimensional network.
Volume 29.01 Å³/atom. Energy +5.9 meV/atom above DFT's lowest, where the learned potential had +3.2 above its own lowest of these.
On the final k-mesh, 3×3×2, the largest force is 0.027 eV/Å.
The gap is 2.61 eV, and the smallest direct one 2.69 eV.
The valence top lies at k = (-0.333, 0.333, 0.000) in the calculated cell's axes, and is 40% Cl p, 36% Au d, 15% Hg d and 7% Au s. Its inverse masses along x, y and z are 0.19, 0.20 and 0.08 per electron mass.
The conduction bottom lies at k = (0.000, 0.000, 0.000) in the calculated cell's axes, and is 35% Hg s, 29% Cl p, 14% Hg d, 12% Cl s and 5% Au d. Its inverse masses along x, y and z are 2.59, 1.36 and 1.35 per electron mass.
The relaxation and the bands in r²SCAN+rVV10 took 3350 s on 60 CPU cores (Intel(R) Xeon(R) Processor).
In our DFT code, on that code's own k-mesh, r²SCAN without rVV10 gives a gap of 2.61 eV and the hybrid with 30.6% exact exchange 4.82 eV. That share is 1/ε∞, with ε∞ = 3.27 from r²SCAN's linear response for F1-1, since this one's own ε∞ wasn't calculated. Adding the shift gives 4.81 eV.

S29, an ordered state of polymorph S2, has 45 atoms in the cell that was calculated.
Relaxed:
P1; a 9.233, b 9.426, c 15.686, α 102.4, β 96.9, γ 94.6
Cs 0.140 0.370 0.772
Cs 0.284 0.827 0.635
Cs 0.438 0.244 0.477
K 0.692 0.106 0.172
K 0.904 0.572 0.057
K 0.576 0.710 0.310
K 0.000 0.951 0.924
Hg 0.218 0.957 0.196
Hg 0.392 0.701 0.020
Hg 0.684 0.173 0.723
Hg 0.298 0.344 0.103
Hg 0.872 0.990 0.527
Hg 0.074 0.649 0.331
Hg 0.958 0.386 0.472
Hg 0.474 0.105 0.913
Hg 0.777 0.636 0.662
Au 0.645 0.597 0.839
Au 0.046 0.134 0.325
Cl 0.911 0.691 0.498
Cl 0.355 0.027 0.056
Cl 0.188 0.332 0.307
Cl 0.742 0.296 0.375
Cl 0.976 0.926 0.115
Cl 0.447 0.236 0.698
Cl 0.452 0.008 0.284
Cl 0.804 0.428 0.856
Cl 0.294 0.758 0.414
Cl 0.481 0.764 0.832
Cl 0.857 0.537 0.244
Cl 0.810 0.325 0.614
Cl 0.545 0.601 0.582
Cl 0.615 0.942 0.512
Cl 0.062 0.288 0.021
Cl 0.117 0.092 0.558
Cl 0.515 0.385 0.203
Cl 0.007 0.701 0.747
Cl 0.237 0.655 0.174
Cl 0.875 0.027 0.740
Cl 0.436 0.404 0.959
Cl 0.151 0.667 0.945
Cl 0.241 0.050 0.827
Cl 0.899 0.933 0.336
Cl 0.721 0.126 0.974
Cl 0.185 0.462 0.561
Cl 0.628 0.757 0.104
Cs has 9 or 10 Cl at 3.37–4.00 Å; K has 7 or 8 Cl at 3.04–3.75 Å; Hg has 2 to 4 Cl at 2.31–2.82 Å (uncounted ones from 2.81); Au has 2 Cl at 2.27–2.30 Å.
By those neighbours, the Cs polyhedra share corners, edges and faces with one another and form sheets; the K polyhedra share corners, edges and faces with one another and form sheets; no two Hg share an anion; no two Au share an anion. All the bonds between cations and anions together form a three-dimensional network.
Volume 29.25 Å³/atom. Energy +6.6 meV/atom above DFT's lowest, where the learned potential had +3.2 above its own lowest of these.
On the final k-mesh, 3×3×2, the largest force is 0.036 eV/Å.
The gap is 2.67 eV, and the smallest direct one 2.74 eV.
The valence top lies at k = (-0.333, 0.333, 0.500) in the calculated cell's axes, and is 47% Cl p, 36% Au d and 13% Hg d. Its inverse masses along x, y and z are 0.25, 0.36 and 0.04 per electron mass.
The conduction bottom lies at k = (0.000, 0.000, 0.000) in the calculated cell's axes, and is 36% Hg s, 28% Cl p, 13% Hg d, 12% Cl s and 6% Au d. Its inverse masses along x, y and z are 2.47, 1.35 and 1.35 per electron mass.
The relaxation and the bands in r²SCAN+rVV10 took 140.13 CPU core-hours.
In our DFT code, on that code's own k-mesh, r²SCAN without rVV10 gives a gap of 2.69 eV and the hybrid with 30.6% exact exchange 4.93 eV. That share is 1/ε∞, with ε∞ = 3.27 from r²SCAN's linear response for F1-1, since this one's own ε∞ wasn't calculated. Adding the shift gives 4.91 eV.

S328, an ordered state, has 45 atoms in the cell that was calculated.
Relaxed:
P1; a 9.313, b 9.430, c 15.658, α 104.1, β 99.7, γ 91.2
Cs 0.100 0.344 0.790
Cs 0.248 0.851 0.624
Cs 0.452 0.276 0.528
K 0.629 0.047 0.191
K 0.752 0.482 0.075
K 0.568 0.625 0.366
K 0.966 0.945 0.928
Hg 0.576 0.549 0.825
Hg 0.189 0.888 0.178
Hg 0.365 0.697 0.995
Hg 0.283 0.327 0.100
Hg 0.826 0.054 0.511
Hg 0.005 0.756 0.345
Hg 0.938 0.402 0.460
Hg 0.481 0.072 0.912
Hg 0.773 0.685 0.658
Au 0.671 0.109 0.712
Au 0.162 0.303 0.272
Cl 0.884 0.711 0.486
Cl 0.326 0.021 0.064
Cl 0.335 0.146 0.304
Cl 0.975 0.449 0.248
Cl 0.963 0.982 0.146
Cl 0.452 0.205 0.731
Cl 0.713 0.299 0.372
Cl 0.791 0.451 0.874
Cl 0.257 0.760 0.396
Cl 0.340 0.612 0.778
Cl 0.772 0.770 0.261
Cl 0.822 0.343 0.606
Cl 0.541 0.643 0.567
Cl 0.582 0.955 0.460
Cl 0.047 0.297 0.015
Cl 0.654 0.839 0.809
Cl 0.520 0.382 0.189
Cl 0.004 0.690 0.745
Cl 0.388 0.741 0.196
Cl 0.891 0.014 0.689
Cl 0.420 0.398 0.960
Cl 0.110 0.664 0.979
Cl 0.240 0.011 0.838
Cl 0.067 0.081 0.480
Cl 0.707 0.139 0.007
Cl 0.176 0.484 0.532
Cl 0.618 0.764 0.020
Cs has 8 or 10 Cl at 3.27–3.88 Å; K has 8 or 9 Cl at 3.10–3.64 Å; Hg has 2 or 3 Cl at 2.32–2.81 Å (uncounted ones from 2.85); Au has 2 Cl at 2.28–2.30 Å.
By those neighbours, the Cs polyhedra share corners, edges and faces with one another and form sheets; the K polyhedra share corners and edges with one another and form sheets; no two Hg share an anion; no two Au share an anion. All the bonds between cations and anions together form a three-dimensional network.
Volume 29.15 Å³/atom. Energy +17.1 meV/atom above DFT's lowest, where the learned potential had +12.4 above its own lowest of these.
On the final k-mesh, 3×3×2, the largest force is 0.037 eV/Å.
The gap is 2.40 eV, and the smallest direct one 2.44 eV.
The valence top lies at k = (0.000, 0.333, 0.500) in the calculated cell's axes, and is 49% Au d, 36% Cl p, 8% Au s and 5% Hg d. Its inverse masses along x, y and z are 0.09, 0.16 and 0.00 per electron mass.
The conduction bottom lies at k = (0.000, 0.000, 0.000) in the calculated cell's axes, and is 36% Hg s, 28% Cl p, 13% Hg d, 13% Cl s and 4% Au d. Its inverse masses along x, y and z are 2.46, 1.19 and 1.31 per electron mass.
The relaxation and the bands in r²SCAN+rVV10 took 79.25 CPU core-hours.
In our DFT code, on that code's own k-mesh, r²SCAN without rVV10 gives a gap of 2.40 eV and the hybrid with 30.6% exact exchange 4.64 eV. That share is 1/ε∞, with ε∞ = 3.27 from r²SCAN's linear response for F1-1, since this one's own ε∞ wasn't calculated. Adding the shift gives 4.64 eV.

S35, an ordered state of polymorph S13, has 45 atoms in the cell that was calculated.
Relaxed:
P1; a 9.201, b 9.441, c 15.709, α 102.7, β 96.1, γ 95.0
Cs 0.729 0.140 0.175
Cs 0.147 0.371 0.773
Cs 0.291 0.823 0.636
K 0.908 0.570 0.061
K 0.577 0.731 0.311
K 0.002 0.945 0.927
K 0.454 0.256 0.488
Hg 0.226 0.964 0.204
Hg 0.395 0.700 0.024
Hg 0.684 0.169 0.727
Hg 0.291 0.345 0.115
Hg 0.875 0.995 0.532
Hg 0.077 0.649 0.337
Hg 0.965 0.390 0.481
Hg 0.466 0.102 0.911
Hg 0.781 0.631 0.664
Au 0.642 0.593 0.841
Au 0.054 0.136 0.336
Cl 0.924 0.696 0.505
Cl 0.360 0.031 0.059
Cl 0.199 0.337 0.323
Cl 0.738 0.310 0.393
Cl 0.990 0.914 0.118
Cl 0.452 0.237 0.693
Cl 0.450 0.033 0.299
Cl 0.803 0.428 0.860
Cl 0.300 0.757 0.417
Cl 0.474 0.754 0.831
Cl 0.859 0.539 0.250
Cl 0.822 0.325 0.622
Cl 0.552 0.591 0.580
Cl 0.617 0.956 0.514
Cl 0.049 0.277 0.044
Cl 0.125 0.087 0.560
Cl 0.509 0.406 0.214
Cl 0.009 0.699 0.750
Cl 0.243 0.662 0.178
Cl 0.872 0.019 0.740
Cl 0.427 0.395 0.968
Cl 0.154 0.663 0.948
Cl 0.233 0.049 0.826
Cl 0.904 0.932 0.341
Cl 0.720 0.115 0.953
Cl 0.200 0.453 0.562
Cl 0.631 0.756 0.104
Cs has 9 or 10 Cl at 3.36–3.98 Å (uncounted ones from 4.06); K has 7 to 9 Cl at 3.01–3.71 Å (uncounted ones from 3.63); Hg has 2 to 4 Cl at 2.31–2.81 Å (uncounted ones from 2.84); Au has 2 Cl at 2.27–2.30 Å.
By those neighbours, the Cs polyhedra share edges and faces with one another and form isolated groups and chains; the K polyhedra share corners and edges with one another and form sheets; no two Hg share an anion; no two Au share an anion. All the bonds between cations and anions together form a three-dimensional network.
Volume 29.23 Å³/atom. Energy +6.8 meV/atom above DFT's lowest, where the learned potential had +3.4 above its own lowest of these.
On the final k-mesh, 3×3×2, the largest force is 0.034 eV/Å.
The gap is 2.68 eV, and the smallest direct one 2.74 eV.
The valence top lies at k = (-0.333, 0.333, 0.500) in the calculated cell's axes, and is 47% Au d, 43% Cl p and 7% Hg d. Its inverse masses along x, y and z are 0.18, 0.17 and 0.03 per electron mass.
The conduction bottom lies at k = (0.000, 0.000, 0.000) in the calculated cell's axes, and is 37% Hg s, 28% Cl p, 13% Hg d, 12% Cl s and 5% Au d. Its inverse masses along x, y and z are 2.57, 1.36 and 1.40 per electron mass.
The relaxation and the bands in r²SCAN+rVV10 took 75 CPU core-hours.
In our DFT code, on that code's own k-mesh, r²SCAN without rVV10 gives a gap of 2.69 eV and the hybrid with 30.6% exact exchange 4.99 eV. That share is 1/ε∞, with ε∞ = 3.27 from r²SCAN's linear response for F1-1, since this one's own ε∞ wasn't calculated. Adding the shift gives 4.98 eV.

S4, an ordered state of polymorph S2, has 45 atoms in the cell that was calculated.
Its relaxation, from the learned potential's structure, with the volume in Å³/atom, the pressure in GPa, the largest force in eV/Å and the energy in meV/atom above the last step's:
29.109 +0.69 0.269 +2.58
29.695 +0.37 0.266 +3.33
28.997 +0.29 0.111 +0.41
29.012 +0.03 0.058 +0.21
29.019 +0.02 0.023 +0.03
28.966 +0.08 0.030 0.00
Relaxed:
P1; a 9.247, b 9.388, c 15.493, α 101.1, β 97.1, γ 94.1
Cs 0.124 0.356 0.767
Cs 0.588 0.685 0.339
Cs 0.996 0.936 0.933
K 0.702 0.100 0.186
K 0.802 0.478 0.051
K 0.268 0.784 0.623
K 0.479 0.263 0.479
Hg 0.633 0.397 0.772
Hg 0.254 0.966 0.210
Hg 0.426 0.716 0.011
Hg 0.323 0.363 0.090
Hg 0.841 0.042 0.570
Hg 0.049 0.870 0.382
Hg 0.962 0.410 0.446
Hg 0.488 0.093 0.906
Hg 0.769 0.656 0.634
Au 0.648 0.896 0.772
Au 0.087 0.455 0.278
Cl 0.907 0.711 0.491
Cl 0.365 0.032 0.059
Cl 0.261 0.301 0.298
Cl 0.921 0.615 0.249
Cl 0.003 0.950 0.156
Cl 0.837 0.525 0.864
Cl 0.480 0.018 0.305
Cl 0.802 0.094 0.762
Cl 0.269 0.775 0.417
Cl 0.436 0.264 0.677
Cl 0.859 0.019 0.365
Cl 0.809 0.350 0.605
Cl 0.532 0.600 0.554
Cl 0.590 0.971 0.535
Cl 0.085 0.311 0.013
Cl 0.099 0.067 0.586
Cl 0.562 0.393 0.166
Cl 0.997 0.726 0.724
Cl 0.300 0.669 0.162
Cl 0.498 0.704 0.790
Cl 0.470 0.394 0.928
Cl 0.197 0.659 0.923
Cl 0.269 0.023 0.808
Cl 0.728 0.348 0.363
Cl 0.724 0.138 0.993
Cl 0.187 0.437 0.538
Cl 0.671 0.775 0.077
Cs has 9 to 11 Cl at 3.29–3.97 Å; K has 7 or 8 Cl at 3.07–3.64 Å; Hg has 2 or 3 Cl at 2.31–2.80 Å (uncounted ones from 2.82); Au has 2 Cl at 2.27–2.29 Å.
By those neighbours, the Cs polyhedra share faces with one another and form isolated groups and chains; the K polyhedra share corners and edges with one another and form chains; no two Hg share an anion; no two Au share an anion. All the bonds between cations and anions together form a three-dimensional network.

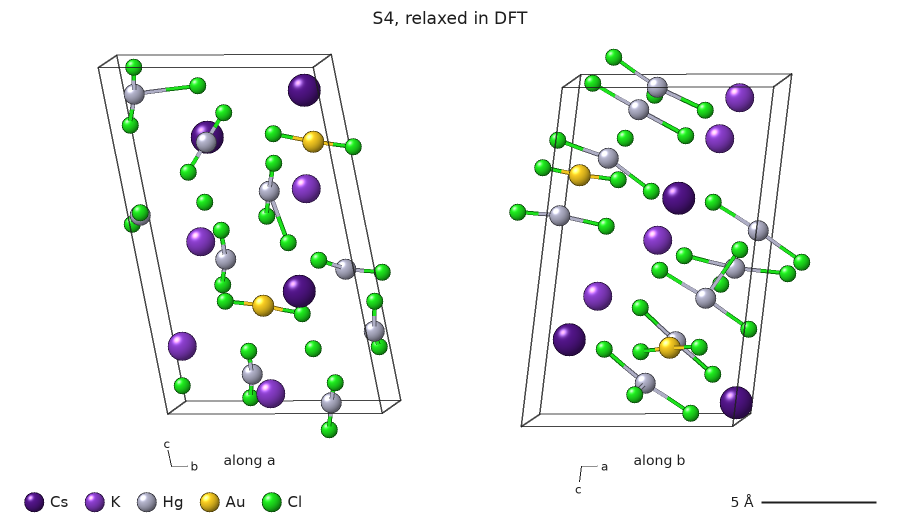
S4, relaxed in DFT, seen along a (left) and along b (right), with its conventional cell outlined. The bonds of Cs and K are left out.

Volume 28.97 Å³/atom. Energy +2.9 meV/atom above DFT's lowest, where the learned potential had +0.6 above its own lowest of these.
On the final k-mesh, 3×3×2, the largest force is 0.029 eV/Å.
The gap is 2.66 eV, and the smallest direct one 2.71 eV.
The valence top lies at k = (-0.333, 0.333, 0.500) in the calculated cell's axes, and is 46% Au d, 43% Cl p and 8% Hg d. Its inverse masses along x, y and z are 0.18, 0.21 and 0.02 per electron mass.
The conduction bottom lies at k = (0.000, 0.000, 0.000) in the calculated cell's axes, and is 36% Hg s, 28% Cl p, 14% Hg d, 12% Cl s and 6% Au d. Its inverse masses along x, y and z are 2.54, 1.32 and 1.33 per electron mass.
The relaxation and the bands in r²SCAN+rVV10 took 74.52 CPU core-hours.
In our DFT code, on that code's own k-mesh, r²SCAN without rVV10 gives a gap of 2.67 eV and the hybrid with 30.6% exact exchange 4.96 eV. That share is 1/ε∞, with ε∞ = 3.27 from r²SCAN's linear response for F1-1, since this one's own ε∞ wasn't calculated. Adding the shift gives 4.94 eV.
The density of states per eV and atom, smeared by 0.1 eV, against the energy in eV from the valence top. An orbital's share counts only what lies in the atoms' spheres. Energies with no states are left out. Columns: total, Cl p, Cs p, Au d, Hg s, Hg d.
-7.0: 0.02 0.00 0.00 0.00 0.00 0.01
-6.8: 0.44 0.04 0.06 0.00 0.00 0.21
-6.6: 0.79 0.07 0.12 0.00 0.01 0.38
-6.4: 1.24 0.07 0.45 0.00 0.01 0.43
-6.2: 1.25 0.04 0.71 0.00 0.00 0.27
-6.0: 1.09 0.03 0.19 0.00 0.00 0.68
-5.8: 2.09 0.05 0.08 0.00 0.00 1.64
-5.6: 2.28 0.04 0.04 0.01 0.00 1.84
-5.4: 1.74 0.02 0.01 0.01 0.00 1.45
-5.2: 0.96 0.01 0.00 0.00 0.00 0.81
-5.0: 0.23 0.02 0.00 0.03 0.00 0.11
-4.8: 0.24 0.05 0.00 0.06 0.00 0.03
-4.6: 0.08 0.02 0.00 0.02 0.00 0.01
-4.4: 0.09 0.01 0.00 0.00 0.01 0.01
-4.2: 0.32 0.05 0.00 0.01 0.05 0.05
-4.0: 0.37 0.06 0.00 0.01 0.05 0.05
-3.8: 0.39 0.06 0.00 0.02 0.06 0.06
-3.6: 0.46 0.07 0.00 0.03 0.06 0.06
-3.4: 0.36 0.06 0.00 0.05 0.03 0.04
-3.2: 0.55 0.13 0.00 0.10 0.02 0.03
-3.0: 0.80 0.22 0.00 0.10 0.01 0.02
-2.8: 0.85 0.26 0.00 0.07 0.01 0.02
-2.6: 0.90 0.29 0.01 0.04 0.01 0.02
-2.4: 0.89 0.29 0.01 0.03 0.01 0.02
-2.2: 0.86 0.28 0.01 0.03 0.01 0.02
-2.0: 1.03 0.32 0.01 0.09 0.01 0.03
-1.8: 1.34 0.40 0.01 0.20 0.01 0.05
-1.6: 1.47 0.48 0.01 0.14 0.00 0.06
-1.4: 1.57 0.54 0.01 0.13 0.00 0.07
-1.2: 1.80 0.63 0.01 0.15 0.00 0.08
-1.0: 1.68 0.63 0.01 0.08 0.00 0.07
-0.8: 1.41 0.53 0.01 0.06 0.01 0.06
-0.6: 0.88 0.32 0.00 0.06 0.01 0.06
-0.4: 0.68 0.22 0.00 0.11 0.01 0.05
-0.2: 0.64 0.18 0.00 0.15 0.01 0.04
0.0: 0.40 0.10 0.00 0.12 0.00 0.02
0.2: 0.02 0.01 0.00 0.01 0.00 0.00
2.6: 0.01 0.00 0.00 0.00 0.00 0.00
2.8: 0.05 0.01 0.00 0.00 0.01 0.00
3.0: 0.17 0.03 0.00 0.00 0.03 0.01
3.2: 0.23 0.05 0.00 0.00 0.05 0.01
3.4: 0.37 0.07 0.00 0.01 0.08 0.02
3.6: 0.40 0.08 0.00 0.01 0.09 0.02
3.8: 0.33 0.07 0.00 0.00 0.08 0.02
4.0: 0.27 0.06 0.00 0.00 0.07 0.01
4.2: 0.14 0.03 0.00 0.00 0.04 0.01
4.4: 0.03 0.01 0.00 0.00 0.01 0.00
4.6: 0.08 0.01 0.00 0.01 0.01 0.00
4.8: 0.14 0.02 0.00 0.01 0.01 0.00
5.0: 0.17 0.02 0.00 0.02 0.01 0.00
5.2: 0.11 0.01 0.00 0.01 0.00 0.00
5.4: 0.10 0.01 0.00 0.00 0.00 0.00
5.6: 0.21 0.01 0.00 0.00 0.01 0.00
5.8: 0.29 0.02 0.00 0.00 0.01 0.00
6.0: 0.34 0.02 0.00 0.00 0.01 0.00

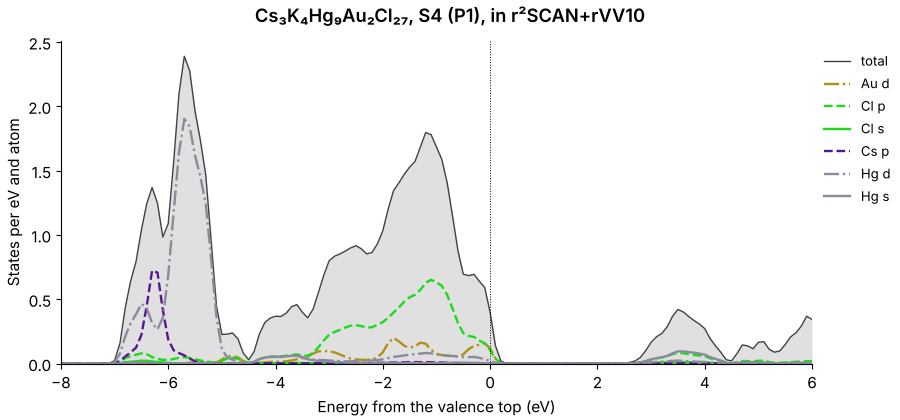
Density of states of S4, smeared by 0.1 eV. The gap on the k-mesh is 2.66 eV. The valence top has most weight on Au d, and the conduction bottom on Hg s. No bands along a path were calculated for this cell of 45 atoms.

S5, an ordered state, has 45 atoms in the cell that was calculated.
Its relaxation, from the learned potential's structure, with the volume in Å³/atom, the pressure in GPa, the largest force in eV/Å and the energy in meV/atom above the last step's:
29.051 +0.69 0.272 +2.47
29.636 +0.37 0.268 +3.16
28.921 +0.13 0.108 +0.21
29.011 +0.03 0.072 +0.13
29.001 +0.06 0.015 0.00
Relaxed:
P1; a 9.245, b 9.381, c 15.536, α 101.2, β 97.1, γ 94.1
Cs 0.128 0.372 0.766
Cs 0.583 0.676 0.336
Cs 0.280 0.804 0.631
K 0.706 0.103 0.179
K 0.950 0.593 0.066
K 0.021 0.968 0.932
K 0.474 0.256 0.477
Hg 0.628 0.381 0.778
Hg 0.255 0.965 0.204
Hg 0.420 0.706 0.010
Hg 0.336 0.354 0.091
Hg 0.834 0.042 0.567
Hg 0.043 0.867 0.381
Hg 0.955 0.406 0.449
Hg 0.499 0.101 0.910
Hg 0.769 0.655 0.641
Au 0.658 0.891 0.780
Au 0.089 0.448 0.281
Cl 0.908 0.713 0.498
Cl 0.375 0.031 0.058
Cl 0.269 0.297 0.294
Cl 0.914 0.602 0.259
Cl 0.007 0.944 0.137
Cl 0.836 0.500 0.868
Cl 0.480 0.013 0.299
Cl 0.810 0.082 0.760
Cl 0.267 0.778 0.408
Cl 0.434 0.253 0.677
Cl 0.850 0.007 0.357
Cl 0.808 0.350 0.607
Cl 0.538 0.591 0.553
Cl 0.584 0.965 0.531
Cl 0.092 0.300 0.023
Cl 0.090 0.083 0.579
Cl 0.581 0.399 0.157
Cl 0.987 0.731 0.740
Cl 0.285 0.661 0.162
Cl 0.510 0.703 0.806
Cl 0.451 0.401 0.925
Cl 0.179 0.681 0.933
Cl 0.267 0.042 0.823
Cl 0.723 0.342 0.365
Cl 0.740 0.139 0.986
Cl 0.187 0.434 0.533
Cl 0.663 0.765 0.080
Cs has 9 or 10 Cl at 3.39–3.88 Å; K has 7 or 8 Cl at 3.03–3.55 Å; Hg has 2 or 3 Cl at 2.31–2.82 Å (uncounted ones from 2.84); Au has 2 Cl at 2.27–2.30 Å.
By those neighbours, the Cs polyhedra share corners, edges and faces with one another and form sheets; the K polyhedra share corners and edges with one another and form sheets; no two Hg share an anion; no two Au share an anion. All the bonds between cations and anions together form a three-dimensional network.

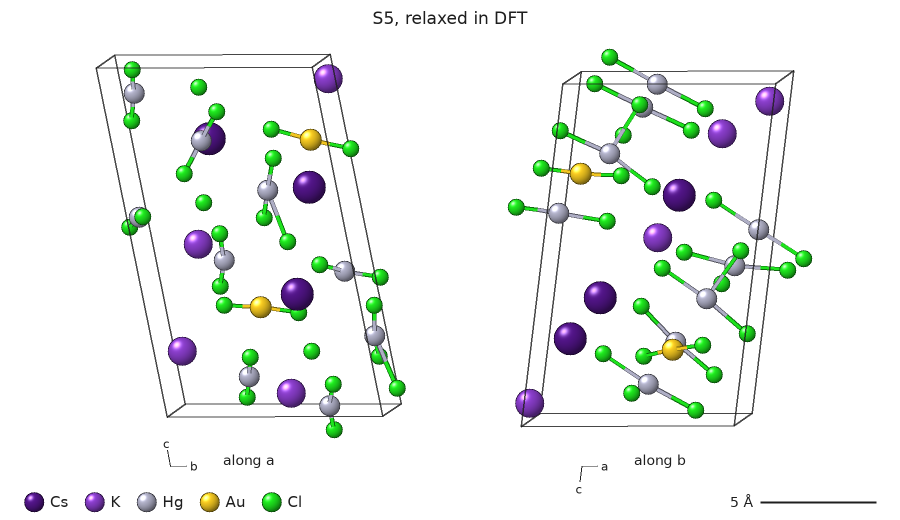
S5, relaxed in DFT, seen along a (left) and along b (right), with its conventional cell outlined. The bonds of Cs and K are left out.

Volume 29.00 Å³/atom. Energy +2.4 meV/atom above DFT's lowest, where the learned potential had +0.6 above its own lowest of these.
On the final k-mesh, 3×3×2, the largest force is 0.016 eV/Å.
The gap is 2.66 eV, and the smallest direct one 2.72 eV.
The valence top lies at k = (-0.333, 0.333, 0.500) in the calculated cell's axes, and is 44% Cl p, 39% Au d and 12% Hg d. Its inverse masses along x, y and z are 0.22, 0.32 and 0.05 per electron mass.
The conduction bottom lies at k = (0.000, 0.000, 0.000) in the calculated cell's axes, and is 36% Hg s, 28% Cl p, 14% Hg d, 12% Cl s and 5% Au d. Its inverse masses along x, y and z are 2.61, 1.31 and 1.30 per electron mass.
The relaxation and the bands in r²SCAN+rVV10 took 5234 s on 60 CPU cores (Intel(R) Xeon(R) Processor).
In our DFT code, on that code's own k-mesh, r²SCAN without rVV10 gives a gap of 2.67 eV and the hybrid with 30.6% exact exchange 4.92 eV. That share is 1/ε∞, with ε∞ = 3.27 from r²SCAN's linear response for F1-1, since this one's own ε∞ wasn't calculated. Adding the shift gives 4.91 eV.
The density of states per eV and atom, smeared by 0.1 eV, against the energy in eV from the valence top. An orbital's share counts only what lies in the atoms' spheres. Energies with no states are left out. Columns: total, Cl p, Cs p, Cs d, Au d, Hg s, Hg p, Hg d.
-7.0: 0.04 0.00 0.01 0.00 0.00 0.00 0.00 0.02
-6.8: 0.39 0.04 0.05 0.00 0.00 0.00 0.00 0.19
-6.6: 0.75 0.06 0.12 0.00 0.00 0.01 0.00 0.37
-6.4: 1.23 0.07 0.47 0.00 0.00 0.01 0.00 0.41
-6.2: 1.33 0.05 0.70 0.00 0.00 0.00 0.00 0.32
-6.0: 1.00 0.03 0.20 0.00 0.00 0.00 0.00 0.60
-5.8: 2.09 0.05 0.08 0.00 0.00 0.00 0.00 1.64
-5.6: 2.14 0.04 0.03 0.00 0.01 0.00 0.00 1.74
-5.4: 1.90 0.03 0.01 0.00 0.01 0.00 0.00 1.59
-5.2: 0.95 0.01 0.00 0.00 0.01 0.00 0.00 0.80
-5.0: 0.26 0.02 0.00 0.00 0.02 0.00 0.00 0.16
-4.8: 0.29 0.05 0.00 0.00 0.07 0.00 0.00 0.05
-4.6: 0.05 0.01 0.00 0.00 0.01 0.00 0.00 0.01
-4.4: 0.07 0.01 0.00 0.00 0.00 0.01 0.00 0.01
-4.2: 0.33 0.05 0.00 0.00 0.01 0.05 0.00 0.05
-4.0: 0.36 0.05 0.00 0.00 0.01 0.05 0.00 0.05
-3.8: 0.39 0.06 0.00 0.00 0.02 0.05 0.00 0.05
-3.6: 0.47 0.07 0.00 0.00 0.03 0.06 0.00 0.06
-3.4: 0.36 0.06 0.00 0.00 0.05 0.03 0.00 0.04
-3.2: 0.56 0.13 0.00 0.00 0.10 0.02 0.02 0.03
-3.0: 0.75 0.21 0.00 0.00 0.09 0.02 0.04 0.02
-2.8: 0.83 0.25 0.00 0.00 0.07 0.01 0.05 0.02
-2.6: 0.89 0.29 0.01 0.00 0.04 0.01 0.05 0.02
-2.4: 0.89 0.29 0.01 0.00 0.03 0.01 0.04 0.02
-2.2: 0.87 0.28 0.01 0.00 0.03 0.01 0.02 0.03
-2.0: 1.04 0.33 0.01 0.00 0.08 0.01 0.02 0.03
-1.8: 1.30 0.38 0.01 0.00 0.19 0.01 0.01 0.05
-1.6: 1.51 0.49 0.01 0.00 0.14 0.01 0.01 0.07
-1.4: 1.61 0.55 0.01 0.00 0.13 0.00 0.01 0.07
-1.2: 1.70 0.59 0.01 0.00 0.15 0.00 0.01 0.08
-1.0: 1.69 0.63 0.01 0.00 0.08 0.00 0.01 0.07
-0.8: 1.49 0.57 0.01 0.00 0.07 0.01 0.01 0.06
-0.6: 0.91 0.33 0.00 0.00 0.06 0.01 0.01 0.06
-0.4: 0.66 0.21 0.00 0.00 0.11 0.01 0.00 0.05
-0.2: 0.72 0.20 0.00 0.00 0.18 0.01 0.00 0.05
0.0: 0.38 0.10 0.00 0.00 0.10 0.00 0.00 0.03
0.2: 0.02 0.01 0.00 0.00 0.00 0.00 0.00 0.00
2.6: 0.01 0.00 0.00 0.00 0.00 0.00 0.00 0.00
2.8: 0.04 0.01 0.00 0.00 0.00 0.01 0.00 0.00
3.0: 0.14 0.03 0.00 0.00 0.00 0.03 0.00 0.01
3.2: 0.24 0.05 0.00 0.00 0.00 0.05 0.00 0.02
3.4: 0.33 0.07 0.00 0.00 0.01 0.07 0.00 0.02
3.6: 0.39 0.08 0.00 0.00 0.01 0.09 0.00 0.02
3.8: 0.37 0.08 0.00 0.00 0.00 0.09 0.01 0.02
4.0: 0.31 0.07 0.00 0.00 0.00 0.08 0.00 0.01
4.2: 0.15 0.03 0.00 0.00 0.00 0.04 0.00 0.01
4.4: 0.02 0.00 0.00 0.00 0.00 0.01 0.00 0.00
4.6: 0.07 0.01 0.00 0.00 0.01 0.00 0.00 0.00
4.8: 0.14 0.02 0.00 0.00 0.01 0.01 0.01 0.00
5.0: 0.18 0.02 0.00 0.00 0.02 0.01 0.01 0.00
5.2: 0.11 0.01 0.00 0.00 0.01 0.00 0.01 0.00
5.4: 0.10 0.01 0.00 0.00 0.00 0.00 0.02 0.00
5.6: 0.19 0.01 0.00 0.00 0.00 0.01 0.04 0.00
5.8: 0.32 0.02 0.00 0.00 0.00 0.01 0.05 0.00
6.0: 0.29 0.02 0.00 0.00 0.00 0.01 0.04 0.00
6.2: 0.27 0.02 0.00 0.00 0.00 0.01 0.05 0.00
6.4: 0.34 0.02 0.00 0.00 0.00 0.01 0.06 0.00
6.6: 0.34 0.02 0.00 0.00 0.00 0.01 0.07 0.00
6.8: 0.35 0.02 0.00 0.01 0.00 0.01 0.07 0.00
7.0: 0.35 0.02 0.00 0.02 0.00 0.00 0.06 0.00
7.2: 0.44 0.02 0.00 0.02 0.00 0.01 0.06 0.00
7.4: 0.52 0.03 0.00 0.03 0.00 0.01 0.06 0.00
7.6: 0.64 0.03 0.00 0.04 0.00 0.00 0.07 0.00
7.8: 0.75 0.04 0.00 0.05 0.00 0.01 0.08 0.00
8.0: 0.74 0.03 0.00 0.06 0.00 0.01 0.07 0.00
8.2: 0.78 0.03 0.00 0.07 0.00 0.00 0.07 0.00
8.4: 0.74 0.03 0.00 0.07 0.00 0.00 0.06 0.00

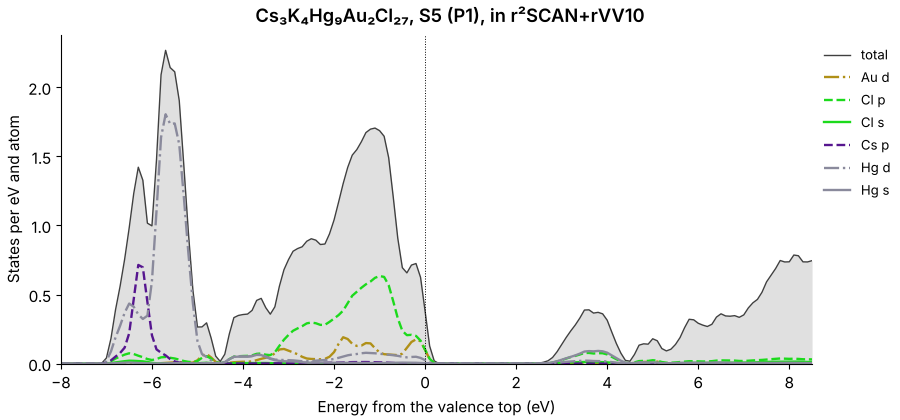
Density of states of S5, smeared by 0.1 eV. The gap on the k-mesh is 2.66 eV. The valence top has most weight on Cl p, and the conduction bottom on Hg s. No bands along a path were calculated for this cell of 45 atoms.

S52, an ordered state, has 45 atoms in the cell that was calculated.
Relaxed:
P1; a 9.129, b 9.265, c 15.692, α 100.4, β 94.9, γ 96.5
Cs 0.120 0.367 0.773
Cs 0.604 0.674 0.351
Cs 0.989 0.934 0.932
K 0.727 0.100 0.181
K 0.837 0.515 0.056
K 0.279 0.805 0.628
K 0.465 0.263 0.493
Hg 0.575 0.559 0.830
Hg 0.236 0.966 0.209
Hg 0.379 0.712 0.024
Hg 0.321 0.347 0.120
Hg 0.880 0.029 0.554
Hg 0.106 0.688 0.341
Hg 0.959 0.396 0.473
Hg 0.493 0.115 0.895
Hg 0.793 0.650 0.646
Au 0.620 0.144 0.728
Au 0.099 0.187 0.341
Cl 0.928 0.707 0.498
Cl 0.354 0.022 0.054
Cl 0.264 0.380 0.322
Cl 0.734 0.324 0.380
Cl 0.990 0.889 0.144
Cl 0.459 0.307 0.700
Cl 0.466 0.051 0.294
Cl 0.803 0.477 0.857
Cl 0.302 0.829 0.432
Cl 0.399 0.717 0.811
Cl 0.908 0.546 0.252
Cl 0.818 0.341 0.614
Cl 0.549 0.614 0.578
Cl 0.624 0.980 0.515
Cl 0.067 0.281 0.078
Cl 0.134 0.087 0.595
Cl 0.575 0.391 0.169
Cl 0.020 0.708 0.735
Cl 0.310 0.669 0.189
Cl 0.788 0.985 0.744
Cl 0.428 0.406 0.947
Cl 0.128 0.626 0.968
Cl 0.262 0.039 0.811
Cl 0.933 0.994 0.362
Cl 0.724 0.160 0.982
Cl 0.199 0.458 0.552
Cl 0.643 0.776 0.045
Cs has 9 to 11 Cl at 3.38–4.06 Å; K has 8 Cl at 3.04–3.73 Å; Hg has 2 or 3 Cl at 2.30–2.81 Å (uncounted ones from 2.82); Au has 2 Cl at 2.28–2.29 Å.
By those neighbours, the Cs polyhedra share corners and edges with one another and form isolated groups and chains; the K polyhedra share edges with one another and form chains; no two Hg share an anion; no two Au share an anion. All the bonds between cations and anions together form a three-dimensional network.
Volume 28.65 Å³/atom. Energy +4.9 meV/atom above DFT's lowest, where the learned potential had +4.3 above its own lowest of these.
On the final k-mesh, 3×3×2, the largest force is 0.011 eV/Å.
The gap is 2.49 eV, and the smallest direct one 2.54 eV.
The valence top lies at k = (0.333, 0.333, 0.000) in the calculated cell's axes, and is 38% Au d, 37% Cl p, 14% Hg d and 8% Au s. Its inverse masses along x, y and z are 0.06, 0.05 and 0.42 per electron mass.
The conduction bottom lies at k = (0.000, 0.000, 0.000) in the calculated cell's axes, and is 36% Hg s, 27% Cl p, 13% Hg d, 12% Cl s and 6% Au d. Its inverse masses along x, y and z are 2.93, 1.35 and 1.19 per electron mass.
The relaxation and the bands in r²SCAN+rVV10 took 100.03 CPU core-hours.
In our DFT code, on that code's own k-mesh, r²SCAN without rVV10 gives a gap of 2.50 eV and the hybrid with 30.6% exact exchange 4.67 eV. That share is 1/ε∞, with ε∞ = 3.27 from r²SCAN's linear response for F1-1, since this one's own ε∞ wasn't calculated. Adding the shift gives 4.66 eV.

S53, an ordered state of polymorph S69, has 45 atoms in the cell that was calculated.
Relaxed:
P1; a 9.277, b 9.331, c 15.795, α 102.2, β 97.9, γ 95.2
Cs 0.850 0.530 0.056
Cs 0.153 0.371 0.771
Cs 0.440 0.255 0.477
K 0.688 0.109 0.173
K 0.565 0.718 0.316
K 0.014 0.941 0.920
K 0.256 0.802 0.633
Hg 0.207 0.954 0.193
Hg 0.379 0.699 0.028
Hg 0.687 0.167 0.717
Hg 0.306 0.343 0.094
Hg 0.885 0.997 0.529
Hg 0.083 0.660 0.347
Hg 0.954 0.385 0.470
Hg 0.477 0.095 0.906
Hg 0.778 0.641 0.665
Au 0.637 0.593 0.829
Au 0.056 0.144 0.324
Cl 0.911 0.690 0.508
Cl 0.353 0.024 0.050
Cl 0.194 0.343 0.301
Cl 0.737 0.278 0.374
Cl 0.969 0.930 0.110
Cl 0.455 0.242 0.694
Cl 0.440 0.015 0.282
Cl 0.809 0.434 0.838
Cl 0.304 0.771 0.432
Cl 0.460 0.747 0.830
Cl 0.856 0.545 0.270
Cl 0.816 0.329 0.610
Cl 0.539 0.624 0.593
Cl 0.629 0.954 0.506
Cl 0.080 0.278 0.002
Cl 0.136 0.079 0.569
Cl 0.522 0.394 0.197
Cl 0.018 0.699 0.744
Cl 0.227 0.653 0.184
Cl 0.876 0.023 0.739
Cl 0.456 0.406 0.956
Cl 0.141 0.651 0.949
Cl 0.250 0.037 0.813
Cl 0.916 0.938 0.339
Cl 0.724 0.120 0.972
Cl 0.186 0.461 0.557
Cl 0.609 0.766 0.118
Cs has 9 or 11 Cl at 3.33–4.05 Å; K has 7 or 8 Cl at 3.11–3.62 Å; Hg has 2 or 3 Cl at 2.32–2.80 Å (uncounted ones from 2.80); Au has 2 Cl at 2.27–2.29 Å.
By those neighbours, the Cs polyhedra share corners and faces with one another and form chains; the K polyhedra share corners and edges with one another and form a three-dimensional network; no two Hg share an anion; no two Au share an anion. All the bonds between cations and anions together form a three-dimensional network.
Volume 29.19 Å³/atom. Energy +7.1 meV/atom above DFT's lowest, where the learned potential had +4.3 above its own lowest of these.
On the final k-mesh, 3×3×2, the largest force is 0.033 eV/Å.
The gap is 2.65 eV, and the smallest direct one 2.69 eV.
The valence top lies at k = (-0.333, 0.333, 0.500) in the calculated cell's axes, and is 42% Au d, 42% Cl p, 10% Hg d and 3% Au s. Its inverse masses along x, y and z are 0.24, 0.24 and 0.00 per electron mass.
The conduction bottom lies at k = (0.000, 0.000, 0.000) in the calculated cell's axes, and is 36% Hg s, 28% Cl p, 14% Hg d, 12% Cl s and 5% Au d. Its inverse masses along x, y and z are 2.52, 1.34 and 1.39 per electron mass.
The relaxation and the bands in r²SCAN+rVV10 took 4795 s on 60 CPU cores (Intel(R) Xeon(R) Processor).
In our DFT code, on that code's own k-mesh, r²SCAN without rVV10 gives a gap of 2.68 eV and the hybrid with 30.6% exact exchange 4.89 eV. That share is 1/ε∞, with ε∞ = 3.27 from r²SCAN's linear response for F1-1, since this one's own ε∞ wasn't calculated. Adding the shift gives 4.87 eV.

S69, an ordered state, has 45 atoms in the cell that was calculated.
Relaxed:
P1; a 9.201, b 9.334, c 15.911, α 101.8, β 97.6, γ 95.2
Cs 0.851 0.547 0.054
Cs 0.157 0.376 0.770
Cs 0.293 0.822 0.635
K 0.686 0.117 0.185
K 0.569 0.717 0.318
K 0.004 0.950 0.921
K 0.434 0.251 0.475
Hg 0.207 0.962 0.198
Hg 0.378 0.708 0.032
Hg 0.677 0.164 0.710
Hg 0.301 0.349 0.095
Hg 0.870 0.992 0.524
Hg 0.074 0.644 0.338
Hg 0.951 0.382 0.470
Hg 0.483 0.109 0.919
Hg 0.782 0.630 0.659
Au 0.647 0.594 0.828
Au 0.043 0.136 0.328
Cl 0.909 0.691 0.502
Cl 0.352 0.032 0.059
Cl 0.196 0.333 0.313
Cl 0.720 0.286 0.385
Cl 0.970 0.942 0.113
Cl 0.444 0.235 0.675
Cl 0.434 0.021 0.294
Cl 0.803 0.417 0.837
Cl 0.296 0.762 0.417
Cl 0.488 0.767 0.832
Cl 0.850 0.525 0.262
Cl 0.828 0.323 0.614
Cl 0.547 0.586 0.576
Cl 0.611 0.956 0.509
Cl 0.079 0.289 0.999
Cl 0.121 0.083 0.552
Cl 0.509 0.395 0.203
Cl 0.013 0.703 0.745
Cl 0.220 0.657 0.178
Cl 0.865 0.018 0.737
Cl 0.460 0.419 0.961
Cl 0.146 0.664 0.944
Cl 0.256 0.054 0.825
Cl 0.891 0.931 0.333
Cl 0.728 0.133 0.987
Cl 0.191 0.453 0.548
Cl 0.606 0.774 0.125
Cs has 9 to 11 Cl at 3.36–4.04 Å; K has 8 Cl at 3.12–3.64 Å; Hg has 2 or 3 Cl at 2.31–2.82 Å (uncounted ones from 2.82); Au has 2 Cl at 2.27–2.30 Å.
By those neighbours, the Cs polyhedra share corners, edges and faces with one another and form sheets; the K polyhedra share corners, edges and faces with one another and form sheets; the Hg polyhedra share corners with one another and form isolated groups; no two Au share an anion. All the bonds between cations and anions together form a three-dimensional network.
Volume 29.25 Å³/atom. Energy +7.6 meV/atom above DFT's lowest, where the learned potential had +4.9 above its own lowest of these.
On the final k-mesh, 3×3×2, the largest force is 0.034 eV/Å.
The gap is 2.70 eV, and the smallest direct one 2.74 eV.
The valence top lies at k = (-0.333, 0.333, 0.500) in the calculated cell's axes, and is 44% Cl p, 38% Au d and 12% Hg d. Its inverse masses along x, y and z are 0.19, 0.31 and 0.02 per electron mass.
The conduction bottom lies at k = (0.000, 0.000, 0.000) in the calculated cell's axes, and is 36% Hg s, 28% Cl p, 14% Hg d, 12% Cl s and 5% Au d. Its inverse masses along x, y and z are 2.47, 1.35 and 1.45 per electron mass.
The relaxation and the bands in r²SCAN+rVV10 took 106.45 CPU core-hours.
In our DFT code, on that code's own k-mesh, r²SCAN without rVV10 gives a gap of 2.73 eV and the hybrid with 30.6% exact exchange 4.96 eV. That share is 1/ε∞, with ε∞ = 3.27 from r²SCAN's linear response for F1-1, since this one's own ε∞ wasn't calculated. Adding the shift gives 4.93 eV.

S7, an ordered state, has 45 atoms in the cell that was calculated.
Its relaxation, from the learned potential's structure, with the volume in Å³/atom, the pressure in GPa, the largest force in eV/Å and the energy in meV/atom above the last step's:
29.044 +0.69 0.272 +2.41
29.629 +0.37 0.264 +3.05
28.970 +0.36 0.133 +0.49
28.965 +0.12 0.050 +0.15
29.031 +0.02 0.018 0.00
Relaxed:
P1; a 9.231, b 9.351, c 15.609, α 100.8, β 97.3, γ 94.2
Cs 0.113 0.357 0.773
Cs 0.580 0.670 0.339
Cs 0.438 0.245 0.483
K 0.700 0.085 0.175
K 0.924 0.580 0.070
K 0.024 0.959 0.919
K 0.249 0.791 0.630
Hg 0.593 0.544 0.840
Hg 0.225 0.964 0.195
Hg 0.384 0.701 0.027
Hg 0.309 0.331 0.098
Hg 0.877 0.022 0.548
Hg 0.085 0.680 0.343
Hg 0.945 0.387 0.470
Hg 0.498 0.092 0.887
Hg 0.778 0.649 0.646
Au 0.632 0.147 0.730
Au 0.071 0.163 0.327
Cl 0.912 0.699 0.499
Cl 0.354 0.017 0.046
Cl 0.220 0.353 0.302
Cl 0.728 0.309 0.370
Cl 0.983 0.930 0.115
Cl 0.458 0.305 0.708
Cl 0.454 0.013 0.285
Cl 0.809 0.441 0.876
Cl 0.288 0.810 0.434
Cl 0.437 0.723 0.815
Cl 0.885 0.545 0.253
Cl 0.808 0.337 0.611
Cl 0.534 0.619 0.577
Cl 0.626 0.960 0.513
Cl 0.067 0.287 0.027
Cl 0.129 0.085 0.585
Cl 0.548 0.373 0.173
Cl 0.001 0.698 0.743
Cl 0.250 0.657 0.181
Cl 0.816 0.998 0.743
Cl 0.429 0.394 0.941
Cl 0.146 0.659 0.947
Cl 0.261 0.032 0.805
Cl 0.920 0.969 0.346
Cl 0.725 0.098 0.975
Cl 0.179 0.457 0.554
Cl 0.631 0.742 0.094
Cs has 9 or 10 Cl at 3.35–4.10 Å (uncounted ones from 4.09); K has 7 or 8 Cl at 3.00–3.53 Å; Hg has 2 or 3 Cl at 2.31–2.77 Å (uncounted ones from 2.81); Au has 2 Cl at 2.28–2.29 Å.
By those neighbours, the Cs polyhedra share corners, edges and faces with one another and form sheets; the K polyhedra share corners and edges with one another and form sheets; no two Hg share an anion; no two Au share an anion. All the bonds between cations and anions together form a three-dimensional network.

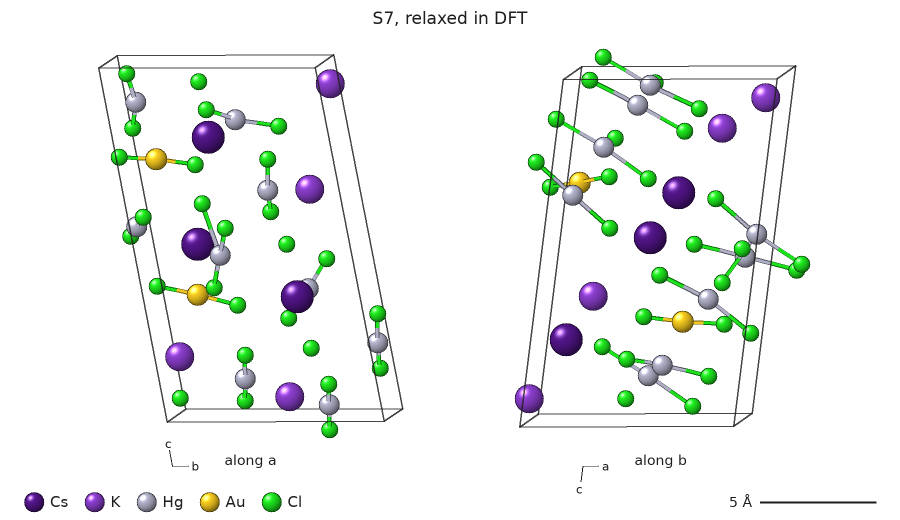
S7, relaxed in DFT, seen along a (left) and along b (right), with its conventional cell outlined. The bonds of Cs and K are left out.

Volume 29.03 Å³/atom. Energy +2.7 meV/atom above DFT's lowest, where the learned potential had +1.1 above its own lowest of these.
On the final k-mesh, 3×3×2, the largest force is 0.017 eV/Å.
The gap is 2.54 eV, and the smallest direct one 2.58 eV.
The valence top lies at k = (0.000, 0.333, 0.500) in the calculated cell's axes, and is 41% Au d, 35% Cl p, 12% Hg d and 10% Au s. Its inverse masses along x, y and z are 0.31, 0.01 and 0.28 per electron mass.
The conduction bottom lies at k = (0.000, 0.000, 0.000) in the calculated cell's axes, and is 35% Hg s, 28% Cl p, 14% Hg d, 12% Cl s and 6% Au d. Its inverse masses along x, y and z are 2.42, 1.30 and 1.13 per electron mass.
The relaxation and the bands in r²SCAN+rVV10 took 3577 s on 60 CPU cores (Intel(R) Xeon(R) Processor).
In our DFT code, on that code's own k-mesh, r²SCAN without rVV10 gives a gap of 2.57 eV and the hybrid with 30.6% exact exchange 4.75 eV. That share is 1/ε∞, with ε∞ = 3.27 from r²SCAN's linear response for F1-1, since this one's own ε∞ wasn't calculated. Adding the shift gives 4.72 eV.
The density of states per eV and atom, smeared by 0.1 eV, against the energy in eV from the valence top. An orbital's share counts only what lies in the atoms' spheres. Energies with no states are left out. Columns: total, Cl p, Cs p, Cs d, Au d, Hg s, Hg p, Hg d.
-7.0: 0.15 0.01 0.02 0.00 0.00 0.00 0.00 0.07
-6.8: 0.61 0.06 0.08 0.00 0.00 0.01 0.00 0.30
-6.6: 1.09 0.09 0.21 0.00 0.00 0.01 0.00 0.51
-6.4: 1.40 0.05 0.76 0.00 0.00 0.00 0.00 0.31
-6.2: 0.95 0.02 0.44 0.00 0.00 0.00 0.00 0.31
-6.0: 1.49 0.03 0.08 0.00 0.00 0.00 0.00 1.14
-5.8: 2.64 0.05 0.06 0.00 0.01 0.00 0.00 2.12
-5.6: 1.87 0.03 0.01 0.00 0.01 0.00 0.00 1.55
-5.4: 1.58 0.02 0.00 0.00 0.01 0.00 0.00 1.34
-5.2: 0.25 0.00 0.00 0.00 0.00 0.00 0.00 0.21
-5.0: 0.20 0.04 0.00 0.00 0.05 0.00 0.00 0.03
-4.8: 0.22 0.04 0.00 0.00 0.06 0.00 0.00 0.02
-4.6: 0.02 0.00 0.00 0.00 0.00 0.00 0.00 0.00
-4.4: 0.11 0.02 0.00 0.00 0.00 0.02 0.00 0.02
-4.2: 0.50 0.07 0.00 0.00 0.02 0.07 0.00 0.07
-4.0: 0.45 0.07 0.00 0.00 0.01 0.07 0.00 0.06
-3.8: 0.44 0.07 0.00 0.00 0.02 0.06 0.00 0.06
-3.6: 0.31 0.05 0.00 0.00 0.03 0.04 0.00 0.04
-3.4: 0.44 0.09 0.00 0.00 0.08 0.02 0.01 0.03
-3.2: 0.65 0.17 0.00 0.00 0.09 0.02 0.03 0.02
-3.0: 0.81 0.24 0.00 0.00 0.08 0.01 0.04 0.02
-2.8: 0.86 0.27 0.00 0.00 0.06 0.01 0.05 0.02
-2.6: 0.92 0.30 0.00 0.00 0.04 0.01 0.04 0.02
-2.4: 0.92 0.30 0.01 0.00 0.04 0.01 0.03 0.02
-2.2: 0.99 0.32 0.01 0.00 0.05 0.01 0.02 0.03
-2.0: 1.20 0.37 0.01 0.00 0.14 0.01 0.02 0.04
-1.8: 1.49 0.45 0.01 0.00 0.20 0.00 0.01 0.06
-1.6: 1.50 0.50 0.01 0.00 0.13 0.00 0.01 0.07
-1.4: 1.56 0.55 0.01 0.00 0.10 0.00 0.01 0.07
-1.2: 1.86 0.68 0.01 0.00 0.11 0.00 0.01 0.08
-1.0: 1.62 0.62 0.01 0.00 0.07 0.00 0.01 0.06
-0.8: 1.07 0.40 0.00 0.00 0.06 0.01 0.01 0.06
-0.6: 0.63 0.21 0.00 0.00 0.08 0.01 0.00 0.05
-0.4: 0.75 0.22 0.00 0.00 0.17 0.01 0.00 0.05
-0.2: 0.51 0.14 0.00 0.00 0.14 0.00 0.00 0.03
0.0: 0.20 0.05 0.00 0.00 0.05 0.00 0.00 0.01
0.2: 0.02 0.00 0.00 0.00 0.00 0.00 0.00 0.00
2.6: 0.02 0.00 0.00 0.00 0.00 0.00 0.00 0.00
2.8: 0.10 0.02 0.00 0.00 0.00 0.02 0.00 0.01
3.0: 0.21 0.04 0.00 0.00 0.00 0.04 0.00 0.01
3.2: 0.33 0.07 0.00 0.00 0.01 0.07 0.00 0.02
3.4: 0.38 0.08 0.00 0.00 0.01 0.09 0.00 0.02
3.6: 0.37 0.07 0.00 0.00 0.01 0.09 0.00 0.02
3.8: 0.31 0.06 0.00 0.00 0.00 0.08 0.00 0.01
4.0: 0.19 0.04 0.00 0.00 0.00 0.05 0.00 0.01
4.2: 0.09 0.02 0.00 0.00 0.00 0.02 0.00 0.00
4.4: 0.02 0.00 0.00 0.00 0.00 0.00 0.00 0.00
4.6: 0.14 0.02 0.00 0.00 0.01 0.01 0.01 0.00
4.8: 0.13 0.02 0.00 0.00 0.01 0.01 0.01 0.00
5.0: 0.16 0.02 0.00 0.00 0.01 0.01 0.01 0.00
5.2: 0.08 0.01 0.00 0.00 0.00 0.00 0.01 0.00
5.4: 0.12 0.01 0.00 0.00 0.00 0.00 0.02 0.00
5.6: 0.30 0.02 0.00 0.00 0.00 0.01 0.05 0.00
5.8: 0.40 0.02 0.00 0.00 0.00 0.01 0.06 0.00
6.0: 0.33 0.02 0.00 0.00 0.00 0.01 0.06 0.00
6.2: 0.26 0.02 0.00 0.00 0.00 0.00 0.05 0.00
6.4: 0.30 0.02 0.00 0.00 0.00 0.01 0.06 0.00
6.6: 0.35 0.02 0.00 0.01 0.00 0.01 0.07 0.00
6.8: 0.36 0.02 0.00 0.01 0.00 0.01 0.07 0.00
7.0: 0.45 0.02 0.00 0.02 0.00 0.01 0.06 0.00
7.2: 0.52 0.03 0.00 0.03 0.00 0.01 0.06 0.00
7.4: 0.58 0.03 0.00 0.04 0.00 0.00 0.07 0.00
7.6: 0.60 0.03 0.00 0.04 0.00 0.00 0.06 0.00
7.8: 0.70 0.03 0.00 0.06 0.00 0.01 0.06 0.00
8.0: 0.72 0.03 0.00 0.06 0.00 0.01 0.06 0.00
8.2: 0.75 0.03 0.00 0.07 0.00 0.00 0.06 0.00
8.4: 0.75 0.03 0.00 0.07 0.00 0.00 0.05 0.00

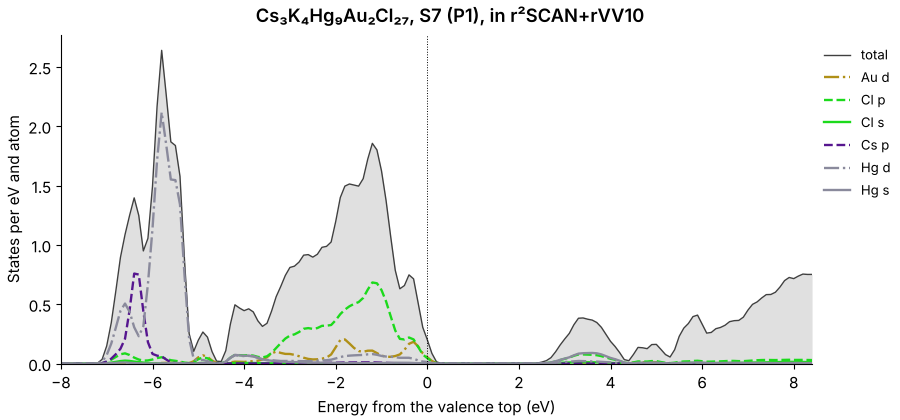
Density of states of S7, smeared by 0.1 eV. The gap on the k-mesh is 2.54 eV. The valence top has most weight on Au d, and the conduction bottom on Hg s. No bands along a path were calculated for this cell of 45 atoms.

S82, an ordered state of polymorph S7, has 45 atoms in the cell that was calculated.
Relaxed:
P1; a 9.167, b 9.446, c 15.805, α 102.3, β 95.6, γ 94.7
Cs 0.114 0.360 0.772
Cs 0.289 0.797 0.633
Cs 0.435 0.214 0.485
K 0.691 0.101 0.171
K 0.918 0.585 0.070
K 0.597 0.630 0.362
K 0.010 0.964 0.923
Hg 0.606 0.547 0.849
Hg 0.220 0.970 0.193
Hg 0.378 0.715 0.021
Hg 0.306 0.348 0.104
Hg 0.878 0.009 0.546
Hg 0.089 0.675 0.335
Hg 0.945 0.377 0.468
Hg 0.493 0.108 0.893
Hg 0.783 0.630 0.640
Au 0.626 0.143 0.729
Au 0.079 0.172 0.330
Cl 0.923 0.689 0.497
Cl 0.351 0.031 0.049
Cl 0.221 0.366 0.305
Cl 0.726 0.312 0.370
Cl 0.978 0.937 0.118
Cl 0.464 0.309 0.712
Cl 0.450 0.015 0.280
Cl 0.809 0.428 0.880
Cl 0.308 0.786 0.417
Cl 0.462 0.731 0.825
Cl 0.869 0.566 0.254
Cl 0.809 0.317 0.607
Cl 0.549 0.582 0.558
Cl 0.629 0.932 0.503
Cl 0.064 0.293 0.035
Cl 0.128 0.084 0.588
Cl 0.544 0.398 0.179
Cl 0.988 0.691 0.746
Cl 0.244 0.663 0.172
Cl 0.798 0.984 0.738
Cl 0.422 0.403 0.945
Cl 0.138 0.671 0.945
Cl 0.254 0.045 0.816
Cl 0.939 0.975 0.353
Cl 0.721 0.116 0.976
Cl 0.178 0.439 0.552
Cl 0.630 0.757 0.075
Cs has 8 to 10 Cl at 3.36–4.00 Å; K has 7 or 8 Cl at 3.02–3.48 Å; Hg has 2 or 3 Cl at 2.31–2.77 Å (uncounted ones from 2.82); Au has 2 Cl at 2.28–2.29 Å.
By those neighbours, the Cs polyhedra share corners, edges and faces with one another and form sheets; the K polyhedra share corners and edges with one another and form sheets; no two Hg share an anion; no two Au share an anion. All the bonds between cations and anions together form a three-dimensional network.
Volume 29.40 Å³/atom. Energy +7.2 meV/atom above DFT's lowest, where the learned potential had +5.4 above its own lowest of these.
On the final k-mesh, 3×3×2, the largest force is 0.033 eV/Å.
The gap is 2.59 eV, and the smallest direct one 2.66 eV.
The valence top lies at k = (0.000, 0.333, 0.500) in the calculated cell's axes, and is 38% Cl p, 35% Au d, 16% Hg d and 8% Au s. Its inverse masses along x, y and z are 0.35, 0.02 and 0.44 per electron mass.
The conduction bottom lies at k = (0.000, 0.000, 0.000) in the calculated cell's axes, and is 36% Hg s, 28% Cl p, 13% Hg d, 12% Cl s and 6% Au d. Its inverse masses along x, y and z are 2.46, 1.34 and 1.20 per electron mass.
The relaxation and the bands in r²SCAN+rVV10 took 3788 s on 60 CPU cores (Intel(R) Xeon(R) Processor).
In our DFT code, on that code's own k-mesh, r²SCAN without rVV10 gives a gap of 2.62 eV and the hybrid with 30.6% exact exchange 4.79 eV. That share is 1/ε∞, with ε∞ = 3.27 from r²SCAN's linear response for F1-1, since this one's own ε∞ wasn't calculated. Adding the shift gives 4.76 eV.

S87, an ordered state, has 45 atoms in the cell that was calculated.
Relaxed:
P1; a 9.160, b 9.336, c 15.693, α 101.0, β 97.3, γ 94.4
Cs 0.139 0.386 0.775
Cs 0.601 0.688 0.343
Cs 0.304 0.822 0.635
K 0.713 0.097 0.189
K 0.804 0.487 0.054
K 0.015 0.957 0.932
K 0.463 0.262 0.488
Hg 0.600 0.559 0.834
Hg 0.233 0.971 0.206
Hg 0.376 0.716 0.032
Hg 0.314 0.348 0.105
Hg 0.873 0.031 0.550
Hg 0.097 0.676 0.334
Hg 0.956 0.394 0.473
Hg 0.495 0.110 0.902
Hg 0.799 0.649 0.641
Au 0.612 0.138 0.735
Au 0.081 0.175 0.337
Cl 0.929 0.712 0.498
Cl 0.354 0.029 0.055
Cl 0.244 0.358 0.314
Cl 0.726 0.327 0.381
Cl 0.990 0.923 0.129
Cl 0.466 0.314 0.700
Cl 0.464 0.037 0.296
Cl 0.814 0.444 0.856
Cl 0.289 0.830 0.421
Cl 0.430 0.730 0.830
Cl 0.897 0.528 0.250
Cl 0.823 0.342 0.615
Cl 0.559 0.601 0.562
Cl 0.617 0.977 0.521
Cl 0.072 0.294 0.034
Cl 0.125 0.103 0.588
Cl 0.559 0.385 0.175
Cl 0.014 0.717 0.745
Cl 0.277 0.661 0.188
Cl 0.760 0.961 0.759
Cl 0.454 0.413 0.948
Cl 0.131 0.657 0.961
Cl 0.253 0.056 0.823
Cl 0.917 0.988 0.355
Cl 0.728 0.128 0.989
Cl 0.199 0.457 0.548
Cl 0.632 0.764 0.087
Cs has 9 or 10 Cl at 3.35–3.90 Å; K has 7 or 8 Cl at 3.04–3.61 Å; Hg has 2 or 3 Cl at 2.30–2.80 Å (uncounted ones from 2.85); Au has 2 Cl at 2.28–2.30 Å.
By those neighbours, the Cs polyhedra share corners, edges and faces with one another and form sheets; the K polyhedra share corners and edges with one another and form sheets; no two Hg share an anion; no two Au share an anion. All the bonds between cations and anions together form a three-dimensional network.
Volume 28.88 Å³/atom. Energy +6.4 meV/atom above DFT's lowest, where the learned potential had +5.5 above its own lowest of these.
On the final k-mesh, 3×3×2, the largest force is 0.032 eV/Å.
The gap is 2.63 eV, and the smallest direct one 2.70 eV.
The valence top lies at k = (-0.333, 0.333, 0.000) in the calculated cell's axes, and is 42% Cl p, 32% Au d, 16% Hg d and 7% Au s. Its inverse masses along x, y and z are 0.21, 0.27 and 0.40 per electron mass.
The conduction bottom lies at k = (0.000, 0.000, 0.000) in the calculated cell's axes, and is 35% Hg s, 28% Cl p, 14% Hg d, 12% Cl s and 6% Au d. Its inverse masses along x, y and z are 2.54, 1.36 and 1.23 per electron mass.
The relaxation and the bands in r²SCAN+rVV10 took 56.48 CPU core-hours.
In our DFT code, on that code's own k-mesh, r²SCAN without rVV10 gives a gap of 2.64 eV and the hybrid with 30.6% exact exchange 4.83 eV. That share is 1/ε∞, with ε∞ = 3.27 from r²SCAN's linear response for F1-1, since this one's own ε∞ wasn't calculated. Adding the shift gives 4.81 eV.
